# The electronic structure of LiCrGaCuCl6, state by state

The nominal charges in LiCrGaCuCl6 are Li +1, Cr +3, Ga +1, Cu +1 and Cl -1. A search with a learned interatomic potential found its low states, of which a few were chosen to stand for the rest. The states were relaxed in DFT (VASP 6.6.1, r²SCAN+rVV10, PAW, a cutoff of 600 eV, no spin-orbit coupling and no U), keeping their symmetry. They were picked by the potential's energies, as the lowest states of the close polymorphs and of some unlike ones, with samples of the orderings, so some low states are left out. The relaxations used a coarser k-mesh than the final energies and bands. Spins started parallel, so other magnetic orders weren't tried here. A structure is given by its space group, its conventional cell in Å and degrees, and one atom of each site, with its Wyckoff position and fractional coordinates. Wave vectors and meshes refer to the primitive cell that was calculated, which isn't always the one printed. An atom's neighbours are those within 1.2 times the distance of its nearest, with each distance scaled by the two atoms' covalent radii, and any within the sum of those radii.

F1-1, one ordering of polymorph F1, has 20 atoms in the cell that was calculated.
Its relaxation, from the learned potential's structure, with the volume in Å³/atom, the pressure in GPa, the largest force in eV/Å and the energy in meV/atom above the last step's:
22.628 -0.17 0.357 +2.37
22.178 +0.34 0.362 +2.41
22.432 +0.07 0.081 +0.23
22.412 +0.10 0.085 +0.31
22.391 +0.11 0.019 0.00
Relaxed:
P1; a 6.255, b 6.258, c 13.338, α 90.1, β 101.1, γ 118.4
Li 0.062 0.996 0.984
Li 0.408 0.650 0.984
Cr 0.261 0.244 0.753
Cr 0.586 0.911 0.751
Ga 0.983 0.444 0.342
Ga 0.842 0.382 0.158
Cu 0.831 0.510 0.620
Cu 0.711 0.827 0.445
Cl 0.825 0.870 0.637
Cl 0.795 0.025 0.093
Cl 0.348 0.973 0.861
Cl 0.488 0.172 0.643
Cl 0.195 0.514 0.642
Cl 0.675 0.660 0.866
Cl 0.469 0.359 0.098
Cl 0.701 0.454 0.424
Cl 0.333 0.798 0.402
Cl 0.036 0.294 0.867
Cl 0.121 0.683 0.084
Cl 0.047 0.144 0.407
Li has 6 Cl at 2.48–2.72 Å; Cr has 6 Cl at 2.37–2.82 Å; Ga has 3 Cl at 2.24–2.28 Å; Cu has 4 Cl at 2.23–2.56 Å.
By those neighbours, the Li polyhedra share edges with one another and form sheets; the Cr polyhedra share edges with one another and form sheets; no two Ga share an anion; the Cu polyhedra share edges with one another and form isolated groups. All the bonds between cations and anions together form sheets.

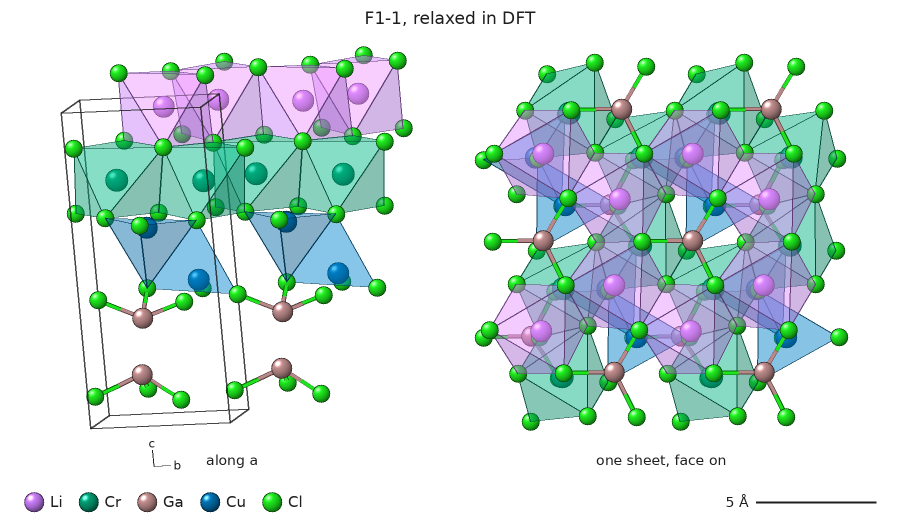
F1-1, relaxed in DFT, seen along a (left) and as one sheet, face on (right), with its conventional cell outlined. Polyhedra are drawn round Li, Cr and Cu.

Volume 22.39 Å³/atom. Energy 0.0 meV/atom above DFT's lowest, where the learned potential had 0.0 above its own lowest of these.
On the final k-mesh, 5×4×2, the largest force is 0.016 eV/Å.
The gap is 1.02 eV, and the smallest direct one 1.06 eV.
The valence top lies at Γ in the up spin, and is 64% Cr d, 19% Cu d and 16% Cl p. Its inverse masses along x, y and z are 0.35, 0.50 and 0.01 per electron mass.
The conduction bottom lies at V in the up spin, and is 83% Cr d and 12% Cl p. Its inverse masses along x, y and z are 0.18, 0.19 and 0.09 per electron mass.
The net moment's size is 8.00 μB for the 20 atoms, with Cr 3.41 in the atoms' spheres.
The relaxation and the bands in r²SCAN+rVV10 took 6585 s on 16 CPU cores (Intel(R) Xeon(R) Processor).
The bands nearest the valence top, in eV from it, for the up spin:
Γ: -1.11 -0.97 -0.92 -0.80 -0.78 -0.69 -0.14 0.00 1.09 1.26 2.04 3.12 3.37 3.51 3.78 4.71
X: -1.11 -0.97 -0.92 -0.80 -0.77 -0.69 -0.14 0.00 1.08 1.26 1.96 3.32 3.41 3.52 3.65 4.60
Y: -1.01 -0.98 -0.93 -0.87 -0.80 -0.73 -0.17 -0.10 1.03 1.18 2.37 3.07 3.36 4.10 4.49 4.65
Z: -1.08 -1.03 -0.94 -0.86 -0.78 -0.70 -0.17 -0.10 1.05 1.17 2.38 3.09 3.30 4.14 4.44 4.69
R: -1.02 -0.96 -0.94 -0.88 -0.74 -0.70 -0.25 -0.05 1.05 1.17 2.42 3.10 3.27 4.16 4.53 4.63
T: -1.02 -0.96 -0.93 -0.89 -0.74 -0.70 -0.25 -0.05 1.05 1.17 2.39 3.15 3.30 4.16 4.44 4.69
U: -1.08 -1.03 -0.94 -0.85 -0.79 -0.70 -0.17 -0.10 1.05 1.17 2.38 3.10 3.31 4.10 4.49 4.60
V: -1.00 -0.98 -0.94 -0.87 -0.79 -0.73 -0.18 -0.09 1.02 1.17 2.38 3.09 3.37 4.06 4.49 4.75
0.1 of the way from Γ to X: -1.11 -0.97 -0.92 -0.80 -0.78 -0.69 -0.14 0.00 1.09 1.26 2.03 3.12 3.37 3.51 3.78 4.70
0.2 of the way from Γ to X: -1.11 -0.97 -0.92 -0.80 -0.78 -0.69 -0.14 0.00 1.09 1.26 2.03 3.14 3.37 3.51 3.78 4.70
0.3 of the way from Γ to X: -1.11 -0.97 -0.92 -0.80 -0.78 -0.69 -0.14 0.00 1.09 1.26 2.02 3.16 3.38 3.51 3.77 4.68
0.4 of the way from Γ to X: -1.11 -0.97 -0.92 -0.80 -0.78 -0.69 -0.14 0.00 1.09 1.26 2.01 3.19 3.38 3.51 3.75 4.67
0.5 of the way from Γ to X: -1.11 -0.97 -0.92 -0.80 -0.78 -0.69 -0.14 0.00 1.09 1.26 2.00 3.22 3.38 3.51 3.73 4.65
0.6 of the way from Γ to X: -1.11 -0.97 -0.92 -0.80 -0.78 -0.69 -0.14 0.00 1.09 1.26 1.98 3.25 3.38 3.51 3.71 4.63
0.7 of the way from Γ to X: -1.11 -0.97 -0.92 -0.80 -0.77 -0.69 -0.14 0.00 1.09 1.26 1.97 3.28 3.39 3.51 3.69 4.62
0.8 of the way from Γ to X: -1.11 -0.97 -0.92 -0.80 -0.77 -0.69 -0.14 0.00 1.08 1.26 1.97 3.30 3.40 3.51 3.67 4.61
0.9 of the way from Γ to X: -1.11 -0.97 -0.92 -0.80 -0.77 -0.69 -0.14 0.00 1.08 1.26 1.96 3.32 3.40 3.52 3.66 4.60
0.1 of the way from Y to Γ: -1.01 -0.98 -0.94 -0.87 -0.80 -0.73 -0.18 -0.10 1.03 1.18 2.37 3.08 3.35 4.11 4.47 4.65
0.2 of the way from Y to Γ: -1.01 -0.97 -0.94 -0.86 -0.80 -0.73 -0.18 -0.10 1.04 1.18 2.38 3.12 3.34 4.14 4.40 4.65
0.3 of the way from Y to Γ: -1.02 -0.96 -0.93 -0.85 -0.80 -0.73 -0.19 -0.09 1.05 1.19 2.37 3.15 3.32 4.17 4.29 4.65
0.4 of the way from Y to Γ: -1.03 -0.96 -0.92 -0.85 -0.80 -0.74 -0.19 -0.09 1.06 1.19 2.35 3.18 3.32 4.10 4.22 4.67
0.5 of the way from Y to Γ: -1.03 -0.95 -0.91 -0.84 -0.79 -0.74 -0.18 -0.08 1.07 1.20 2.31 3.18 3.33 3.95 4.18 4.73
0.6 of the way from Y to Γ: -1.04 -0.95 -0.91 -0.84 -0.79 -0.74 -0.17 -0.06 1.08 1.22 2.24 3.17 3.35 3.80 4.10 4.80
0.7 of the way from Y to Γ: -1.06 -0.95 -0.92 -0.83 -0.79 -0.72 -0.15 -0.04 1.09 1.23 2.17 3.15 3.36 3.67 3.99 4.86
0.8 of the way from Y to Γ: -1.07 -0.95 -0.92 -0.81 -0.79 -0.71 -0.14 -0.02 1.09 1.25 2.10 3.14 3.37 3.58 3.89 4.81
0.9 of the way from Y to Γ: -1.09 -0.96 -0.92 -0.80 -0.78 -0.70 -0.14 -0.01 1.09 1.26 2.05 3.12 3.37 3.53 3.81 4.73
0.1 of the way from Γ to Z: -1.10 -0.96 -0.92 -0.81 -0.78 -0.70 -0.14 -0.01 1.09 1.26 2.05 3.12 3.39 3.52 3.81 4.73
0.2 of the way from Γ to Z: -1.08 -0.95 -0.92 -0.83 -0.78 -0.70 -0.14 -0.03 1.09 1.25 2.10 3.12 3.41 3.57 3.87 4.80
0.3 of the way from Γ to Z: -1.07 -0.94 -0.92 -0.85 -0.78 -0.70 -0.15 -0.05 1.08 1.24 2.16 3.12 3.41 3.67 3.97 4.88
0.4 of the way from Γ to Z: -1.06 -0.95 -0.91 -0.86 -0.79 -0.71 -0.16 -0.07 1.08 1.23 2.23 3.14 3.39 3.81 4.07 4.86
0.5 of the way from Γ to Z: -1.07 -0.97 -0.92 -0.85 -0.79 -0.71 -0.17 -0.08 1.07 1.21 2.30 3.16 3.35 3.97 4.17 4.79
0.6 of the way from Γ to Z: -1.07 -0.99 -0.93 -0.85 -0.78 -0.71 -0.18 -0.09 1.07 1.20 2.34 3.18 3.31 4.11 4.23 4.73
0.7 of the way from Γ to Z: -1.08 -1.01 -0.94 -0.86 -0.78 -0.70 -0.18 -0.10 1.06 1.19 2.37 3.17 3.28 4.18 4.30 4.70
0.8 of the way from Γ to Z: -1.08 -1.02 -0.94 -0.86 -0.78 -0.70 -0.18 -0.10 1.05 1.18 2.38 3.14 3.28 4.17 4.38 4.69
0.9 of the way from Γ to Z: -1.08 -1.03 -0.94 -0.86 -0.78 -0.70 -0.18 -0.10 1.05 1.17 2.38 3.11 3.30 4.15 4.43 4.69
0.1 of the way from R to Γ: -1.02 -0.96 -0.93 -0.88 -0.74 -0.71 -0.25 -0.05 1.05 1.17 2.42 3.11 3.28 4.16 4.51 4.65
0.2 of the way from R to Γ: -1.03 -0.97 -0.93 -0.88 -0.75 -0.71 -0.24 -0.05 1.04 1.17 2.41 3.12 3.29 4.18 4.46 4.69
0.3 of the way from R to Γ: -1.03 -0.97 -0.92 -0.87 -0.77 -0.72 -0.22 -0.04 1.03 1.17 2.40 3.12 3.32 4.18 4.38 4.74
0.4 of the way from R to Γ: -1.04 -0.96 -0.92 -0.86 -0.78 -0.72 -0.20 -0.04 1.03 1.16 2.37 3.12 3.37 4.11 4.29 4.78
0.5 of the way from R to Γ: -1.05 -0.95 -0.91 -0.85 -0.80 -0.72 -0.18 -0.03 1.04 1.17 2.32 3.11 3.41 3.97 4.21 4.83
0.6 of the way from R to Γ: -1.07 -0.94 -0.90 -0.85 -0.80 -0.71 -0.17 -0.03 1.06 1.18 2.25 3.10 3.44 3.81 4.10 4.87
0.7 of the way from R to Γ: -1.08 -0.95 -0.91 -0.84 -0.79 -0.71 -0.15 -0.02 1.07 1.20 2.18 3.10 3.47 3.65 3.99 4.87
0.8 of the way from R to Γ: -1.09 -0.96 -0.91 -0.82 -0.79 -0.70 -0.14 -0.01 1.08 1.23 2.11 3.10 3.46 3.54 3.89 4.80
0.9 of the way from R to Γ: -1.10 -0.97 -0.92 -0.81 -0.78 -0.70 -0.14 0.00 1.09 1.25 2.06 3.11 3.40 3.51 3.81 4.73
0.1 of the way from Γ to T: -1.10 -0.97 -0.92 -0.81 -0.78 -0.70 -0.14 0.00 1.09 1.25 2.05 3.11 3.41 3.51 3.81 4.73
0.2 of the way from Γ to T: -1.09 -0.96 -0.91 -0.82 -0.79 -0.70 -0.14 -0.01 1.08 1.23 2.10 3.10 3.47 3.54 3.88 4.79
0.3 of the way from Γ to T: -1.08 -0.95 -0.90 -0.84 -0.79 -0.71 -0.15 -0.01 1.07 1.20 2.17 3.10 3.47 3.67 3.98 4.87
0.4 of the way from Γ to T: -1.07 -0.95 -0.90 -0.85 -0.80 -0.71 -0.17 -0.03 1.05 1.18 2.25 3.10 3.45 3.84 4.10 4.88
0.5 of the way from Γ to T: -1.05 -0.95 -0.91 -0.85 -0.80 -0.72 -0.18 -0.03 1.04 1.17 2.31 3.12 3.42 4.01 4.20 4.83
0.6 of the way from Γ to T: -1.04 -0.96 -0.92 -0.85 -0.78 -0.72 -0.20 -0.04 1.03 1.17 2.36 3.13 3.39 4.14 4.30 4.78
0.7 of the way from Γ to T: -1.03 -0.97 -0.92 -0.87 -0.76 -0.72 -0.22 -0.05 1.03 1.17 2.39 3.15 3.35 4.19 4.38 4.74
0.8 of the way from Γ to T: -1.03 -0.97 -0.92 -0.88 -0.75 -0.71 -0.24 -0.05 1.04 1.17 2.39 3.15 3.32 4.18 4.43 4.72
0.9 of the way from Γ to T: -1.02 -0.96 -0.93 -0.88 -0.74 -0.71 -0.25 -0.05 1.05 1.17 2.39 3.15 3.30 4.17 4.44 4.70
0.1 of the way from U to Γ: -1.08 -1.03 -0.94 -0.85 -0.78 -0.70 -0.18 -0.10 1.05 1.17 2.38 3.11 3.30 4.11 4.47 4.61
0.2 of the way from U to Γ: -1.08 -1.02 -0.94 -0.86 -0.78 -0.70 -0.18 -0.10 1.06 1.17 2.38 3.15 3.29 4.14 4.41 4.63
0.3 of the way from U to Γ: -1.07 -1.01 -0.94 -0.86 -0.78 -0.71 -0.19 -0.10 1.06 1.18 2.37 3.18 3.28 4.16 4.30 4.66
0.4 of the way from U to Γ: -1.07 -0.99 -0.93 -0.85 -0.78 -0.71 -0.19 -0.09 1.07 1.19 2.35 3.19 3.30 4.11 4.21 4.70
0.5 of the way from U to Γ: -1.07 -0.97 -0.92 -0.86 -0.79 -0.71 -0.18 -0.09 1.08 1.21 2.30 3.17 3.34 3.96 4.14 4.78
0.6 of the way from U to Γ: -1.07 -0.95 -0.91 -0.86 -0.79 -0.71 -0.16 -0.07 1.08 1.22 2.24 3.16 3.37 3.81 4.06 4.86
0.7 of the way from U to Γ: -1.07 -0.94 -0.92 -0.85 -0.78 -0.70 -0.15 -0.05 1.09 1.24 2.17 3.14 3.40 3.67 3.96 4.90
0.8 of the way from U to Γ: -1.08 -0.95 -0.92 -0.83 -0.78 -0.70 -0.14 -0.03 1.09 1.25 2.10 3.13 3.40 3.57 3.87 4.81
0.9 of the way from U to Γ: -1.10 -0.96 -0.92 -0.81 -0.78 -0.70 -0.14 -0.01 1.09 1.26 2.05 3.12 3.38 3.52 3.81 4.73
0.1 of the way from Γ to V: -1.09 -0.97 -0.92 -0.80 -0.78 -0.70 -0.14 -0.01 1.09 1.26 2.05 3.13 3.37 3.53 3.81 4.73
0.2 of the way from Γ to V: -1.07 -0.96 -0.92 -0.81 -0.79 -0.71 -0.14 -0.02 1.09 1.25 2.10 3.15 3.36 3.58 3.89 4.80
0.3 of the way from Γ to V: -1.05 -0.94 -0.92 -0.83 -0.79 -0.72 -0.15 -0.04 1.08 1.23 2.16 3.17 3.35 3.67 3.99 4.84
0.4 of the way from Γ to V: -1.04 -0.94 -0.91 -0.84 -0.80 -0.74 -0.16 -0.06 1.08 1.22 2.23 3.19 3.33 3.80 4.10 4.78
0.5 of the way from Γ to V: -1.03 -0.95 -0.91 -0.84 -0.80 -0.74 -0.17 -0.07 1.07 1.21 2.30 3.20 3.32 3.94 4.19 4.70
0.6 of the way from Γ to V: -1.02 -0.95 -0.93 -0.85 -0.80 -0.74 -0.18 -0.08 1.06 1.20 2.35 3.20 3.32 4.08 4.24 4.67
0.7 of the way from Γ to V: -1.02 -0.96 -0.94 -0.86 -0.80 -0.73 -0.19 -0.09 1.04 1.19 2.37 3.17 3.33 4.13 4.30 4.68
0.8 of the way from Γ to V: -1.01 -0.97 -0.94 -0.87 -0.80 -0.73 -0.18 -0.09 1.03 1.18 2.38 3.13 3.35 4.10 4.39 4.70
0.9 of the way from Γ to V: -1.01 -0.98 -0.94 -0.87 -0.79 -0.73 -0.18 -0.09 1.02 1.18 2.38 3.10 3.37 4.07 4.46 4.73
The bands nearest the valence top, in eV from it, for the down spin:
Γ: -1.19 -1.16 -1.11 -0.95 -0.91 -0.81 -0.78 -0.72 2.03 2.69 3.01 3.09 3.13 3.18 3.24 3.31
X: -1.19 -1.16 -1.10 -0.95 -0.91 -0.81 -0.77 -0.72 1.94 2.71 3.02 3.12 3.15 3.18 3.24 3.30
Y: -1.25 -1.20 -1.09 -1.04 -1.00 -0.94 -0.82 -0.80 2.34 2.55 2.69 2.93 3.02 3.05 3.21 3.29
Z: -1.27 -1.17 -1.12 -1.08 -0.96 -0.94 -0.85 -0.79 2.37 2.51 2.70 2.92 3.01 3.09 3.20 3.26
R: -1.23 -1.21 -1.05 -1.04 -0.99 -0.95 -0.84 -0.74 2.32 2.41 2.82 2.93 3.05 3.16 3.26 3.33
T: -1.23 -1.21 -1.04 -1.04 -0.99 -0.94 -0.84 -0.74 2.23 2.48 2.82 2.98 3.04 3.16 3.24 3.32
U: -1.27 -1.16 -1.12 -1.07 -0.97 -0.94 -0.85 -0.79 2.33 2.54 2.69 2.93 3.01 3.04 3.19 3.31
V: -1.25 -1.19 -1.09 -1.04 -1.00 -0.94 -0.82 -0.80 2.36 2.51 2.69 2.87 3.02 3.13 3.16 3.28
0.1 of the way from Γ to X: -1.19 -1.16 -1.11 -0.95 -0.91 -0.81 -0.78 -0.72 2.03 2.69 3.01 3.09 3.13 3.18 3.24 3.31
0.2 of the way from Γ to X: -1.19 -1.16 -1.11 -0.95 -0.91 -0.81 -0.78 -0.72 2.02 2.69 3.01 3.09 3.13 3.18 3.24 3.31
0.3 of the way from Γ to X: -1.19 -1.16 -1.11 -0.95 -0.91 -0.81 -0.78 -0.72 2.01 2.69 3.01 3.10 3.13 3.19 3.24 3.30
0.4 of the way from Γ to X: -1.19 -1.16 -1.11 -0.95 -0.91 -0.81 -0.77 -0.72 2.00 2.70 3.01 3.10 3.13 3.19 3.24 3.30
0.5 of the way from Γ to X: -1.19 -1.16 -1.11 -0.95 -0.91 -0.81 -0.77 -0.72 1.98 2.70 3.01 3.11 3.14 3.19 3.24 3.30
0.6 of the way from Γ to X: -1.19 -1.16 -1.10 -0.95 -0.91 -0.81 -0.77 -0.72 1.97 2.70 3.01 3.12 3.14 3.19 3.25 3.30
0.7 of the way from Γ to X: -1.19 -1.16 -1.10 -0.95 -0.91 -0.81 -0.77 -0.72 1.96 2.71 3.02 3.12 3.15 3.18 3.25 3.30
0.8 of the way from Γ to X: -1.19 -1.16 -1.10 -0.95 -0.91 -0.81 -0.77 -0.72 1.95 2.71 3.02 3.12 3.15 3.18 3.24 3.30
0.9 of the way from Γ to X: -1.19 -1.16 -1.10 -0.95 -0.91 -0.81 -0.77 -0.72 1.94 2.71 3.02 3.12 3.15 3.18 3.24 3.30
0.1 of the way from Y to Γ: -1.25 -1.19 -1.09 -1.04 -1.00 -0.94 -0.82 -0.79 2.34 2.56 2.69 2.93 3.02 3.05 3.21 3.29
0.2 of the way from Y to Γ: -1.24 -1.19 -1.09 -1.03 -0.99 -0.93 -0.82 -0.79 2.34 2.60 2.69 2.95 3.03 3.07 3.21 3.29
0.3 of the way from Y to Γ: -1.23 -1.18 -1.09 -1.03 -0.99 -0.92 -0.82 -0.79 2.33 2.64 2.71 2.98 3.04 3.09 3.22 3.28
0.4 of the way from Y to Γ: -1.22 -1.18 -1.10 -1.01 -0.98 -0.91 -0.81 -0.78 2.31 2.67 2.75 3.00 3.06 3.10 3.22 3.27
0.5 of the way from Y to Γ: -1.21 -1.17 -1.10 -1.00 -0.98 -0.89 -0.81 -0.78 2.27 2.69 2.81 3.02 3.08 3.11 3.22 3.27
0.6 of the way from Y to Γ: -1.20 -1.17 -1.10 -0.99 -0.96 -0.86 -0.79 -0.77 2.22 2.69 2.88 3.05 3.10 3.13 3.22 3.27
0.7 of the way from Y to Γ: -1.20 -1.16 -1.10 -0.98 -0.94 -0.84 -0.78 -0.76 2.15 2.69 2.93 3.08 3.11 3.13 3.22 3.26
0.8 of the way from Y to Γ: -1.20 -1.16 -1.11 -0.96 -0.93 -0.82 -0.78 -0.74 2.09 2.69 2.97 3.10 3.12 3.14 3.23 3.27
0.9 of the way from Y to Γ: -1.19 -1.16 -1.11 -0.96 -0.92 -0.81 -0.78 -0.72 2.05 2.69 3.00 3.09 3.12 3.17 3.23 3.29
0.1 of the way from Γ to Z: -1.19 -1.16 -1.11 -0.96 -0.92 -0.82 -0.78 -0.72 2.05 2.69 3.00 3.08 3.13 3.17 3.23 3.30
0.2 of the way from Γ to Z: -1.20 -1.16 -1.11 -0.97 -0.93 -0.84 -0.78 -0.73 2.09 2.70 2.98 3.06 3.13 3.15 3.22 3.29
0.3 of the way from Γ to Z: -1.20 -1.15 -1.11 -0.98 -0.94 -0.87 -0.78 -0.74 2.14 2.71 2.95 3.03 3.11 3.15 3.21 3.28
0.4 of the way from Γ to Z: -1.21 -1.15 -1.11 -1.00 -0.96 -0.90 -0.79 -0.76 2.21 2.72 2.89 3.01 3.09 3.15 3.20 3.27
0.5 of the way from Γ to Z: -1.22 -1.14 -1.11 -1.02 -0.97 -0.92 -0.80 -0.77 2.26 2.72 2.81 2.99 3.07 3.15 3.20 3.27
0.6 of the way from Γ to Z: -1.23 -1.14 -1.12 -1.04 -0.97 -0.94 -0.82 -0.78 2.31 2.70 2.74 2.98 3.04 3.14 3.21 3.26
0.7 of the way from Γ to Z: -1.25 -1.14 -1.12 -1.06 -0.97 -0.94 -0.83 -0.78 2.34 2.64 2.72 2.96 3.03 3.13 3.22 3.26
0.8 of the way from Γ to Z: -1.26 -1.15 -1.12 -1.07 -0.97 -0.94 -0.84 -0.79 2.36 2.57 2.71 2.94 3.02 3.11 3.21 3.26
0.9 of the way from Γ to Z: -1.26 -1.16 -1.12 -1.08 -0.97 -0.94 -0.85 -0.79 2.37 2.53 2.70 2.92 3.01 3.09 3.20 3.26
0.1 of the way from R to Γ: -1.23 -1.20 -1.06 -1.03 -0.98 -0.95 -0.84 -0.74 2.33 2.41 2.82 2.93 3.04 3.16 3.26 3.33
0.2 of the way from R to Γ: -1.22 -1.20 -1.06 -1.03 -0.98 -0.95 -0.84 -0.75 2.37 2.42 2.84 2.93 3.03 3.16 3.26 3.33
0.3 of the way from R to Γ: -1.22 -1.19 -1.07 -1.02 -0.97 -0.95 -0.83 -0.75 2.38 2.46 2.86 2.93 3.02 3.15 3.25 3.31
0.4 of the way from R to Γ: -1.21 -1.18 -1.09 -1.00 -0.97 -0.94 -0.82 -0.76 2.35 2.54 2.87 2.94 3.04 3.14 3.25 3.29
0.5 of the way from R to Γ: -1.21 -1.18 -1.09 -0.98 -0.97 -0.92 -0.81 -0.76 2.30 2.62 2.88 2.97 3.06 3.13 3.23 3.26
0.6 of the way from R to Γ: -1.20 -1.17 -1.10 -0.97 -0.96 -0.89 -0.80 -0.75 2.24 2.69 2.89 3.01 3.08 3.12 3.21 3.27
0.7 of the way from R to Γ: -1.20 -1.17 -1.10 -0.97 -0.94 -0.86 -0.79 -0.74 2.16 2.72 2.91 3.04 3.10 3.12 3.20 3.28
0.8 of the way from R to Γ: -1.20 -1.16 -1.10 -0.96 -0.93 -0.83 -0.78 -0.73 2.10 2.71 2.95 3.07 3.11 3.13 3.21 3.29
0.9 of the way from R to Γ: -1.19 -1.16 -1.11 -0.96 -0.92 -0.81 -0.78 -0.72 2.05 2.70 2.99 3.09 3.12 3.17 3.23 3.30
0.1 of the way from Γ to T: -1.19 -1.16 -1.11 -0.96 -0.92 -0.81 -0.78 -0.72 2.05 2.70 2.99 3.09 3.12 3.17 3.23 3.31
0.2 of the way from Γ to T: -1.20 -1.16 -1.10 -0.96 -0.93 -0.83 -0.78 -0.73 2.09 2.72 2.95 3.07 3.12 3.14 3.20 3.29
0.3 of the way from Γ to T: -1.20 -1.17 -1.10 -0.97 -0.94 -0.86 -0.79 -0.74 2.15 2.73 2.91 3.04 3.11 3.13 3.18 3.27
0.4 of the way from Γ to T: -1.20 -1.17 -1.10 -0.97 -0.96 -0.89 -0.80 -0.75 2.21 2.71 2.89 3.01 3.09 3.13 3.19 3.25
0.5 of the way from Γ to T: -1.21 -1.18 -1.09 -0.98 -0.97 -0.92 -0.81 -0.76 2.26 2.65 2.89 2.97 3.07 3.14 3.22 3.24
0.6 of the way from Γ to T: -1.21 -1.18 -1.08 -1.00 -0.97 -0.94 -0.82 -0.76 2.29 2.59 2.89 2.95 3.05 3.16 3.21 3.27
0.7 of the way from Γ to T: -1.22 -1.19 -1.07 -1.01 -0.97 -0.95 -0.83 -0.75 2.28 2.54 2.87 2.96 3.03 3.18 3.21 3.31
0.8 of the way from Γ to T: -1.22 -1.20 -1.06 -1.03 -0.98 -0.95 -0.83 -0.75 2.26 2.50 2.84 2.98 3.03 3.18 3.22 3.33
0.9 of the way from Γ to T: -1.23 -1.21 -1.05 -1.03 -0.99 -0.95 -0.84 -0.74 2.24 2.48 2.82 2.98 3.03 3.17 3.23 3.33
0.1 of the way from U to Γ: -1.26 -1.16 -1.12 -1.07 -0.97 -0.94 -0.85 -0.79 2.33 2.56 2.69 2.94 3.01 3.05 3.19 3.31
0.2 of the way from U to Γ: -1.26 -1.15 -1.12 -1.07 -0.97 -0.95 -0.84 -0.78 2.33 2.60 2.70 2.95 3.02 3.07 3.20 3.31
0.3 of the way from U to Γ: -1.25 -1.14 -1.12 -1.06 -0.97 -0.94 -0.83 -0.78 2.33 2.65 2.71 2.97 3.03 3.09 3.20 3.31
0.4 of the way from U to Γ: -1.23 -1.14 -1.11 -1.04 -0.98 -0.94 -0.82 -0.78 2.30 2.69 2.76 2.99 3.04 3.11 3.21 3.30
0.5 of the way from U to Γ: -1.22 -1.14 -1.11 -1.02 -0.97 -0.92 -0.80 -0.77 2.26 2.69 2.83 3.01 3.06 3.12 3.21 3.29
0.6 of the way from U to Γ: -1.21 -1.15 -1.11 -1.00 -0.96 -0.90 -0.79 -0.76 2.21 2.70 2.90 3.02 3.09 3.13 3.21 3.28
0.7 of the way from U to Γ: -1.20 -1.15 -1.11 -0.98 -0.94 -0.87 -0.78 -0.74 2.15 2.70 2.95 3.04 3.11 3.14 3.22 3.28
0.8 of the way from U to Γ: -1.20 -1.16 -1.11 -0.97 -0.93 -0.84 -0.78 -0.73 2.09 2.69 2.98 3.07 3.13 3.15 3.22 3.28
0.9 of the way from U to Γ: -1.19 -1.16 -1.11 -0.96 -0.92 -0.82 -0.78 -0.72 2.05 2.69 3.00 3.08 3.13 3.17 3.23 3.29
0.1 of the way from Γ to V: -1.19 -1.16 -1.11 -0.96 -0.92 -0.81 -0.78 -0.72 2.05 2.69 3.00 3.09 3.12 3.17 3.24 3.29
0.2 of the way from Γ to V: -1.20 -1.16 -1.10 -0.96 -0.93 -0.82 -0.78 -0.74 2.09 2.70 2.97 3.09 3.12 3.14 3.24 3.27
0.3 of the way from Γ to V: -1.20 -1.16 -1.10 -0.97 -0.94 -0.84 -0.79 -0.75 2.14 2.70 2.93 3.06 3.11 3.13 3.24 3.28
0.4 of the way from Γ to V: -1.21 -1.17 -1.10 -0.99 -0.96 -0.86 -0.80 -0.77 2.21 2.71 2.87 3.02 3.08 3.14 3.23 3.30
0.5 of the way from Γ to V: -1.21 -1.17 -1.10 -1.00 -0.97 -0.89 -0.81 -0.78 2.26 2.71 2.80 2.98 3.06 3.14 3.22 3.32
0.6 of the way from Γ to V: -1.22 -1.18 -1.10 -1.01 -0.98 -0.91 -0.82 -0.79 2.31 2.69 2.74 2.95 3.05 3.14 3.21 3.33
0.7 of the way from Γ to V: -1.23 -1.18 -1.09 -1.03 -0.99 -0.92 -0.82 -0.79 2.34 2.63 2.71 2.92 3.03 3.14 3.20 3.31
0.8 of the way from Γ to V: -1.24 -1.19 -1.09 -1.03 -0.99 -0.93 -0.82 -0.80 2.35 2.57 2.70 2.90 3.02 3.14 3.18 3.29
0.9 of the way from Γ to V: -1.24 -1.19 -1.09 -1.04 -1.00 -0.94 -0.82 -0.80 2.36 2.53 2.69 2.88 3.02 3.13 3.16 3.29
The density of states per eV and atom, smeared by 0.1 eV, against the energy in eV from the valence top. An orbital's share counts only what lies in the atoms' spheres. Energies with no states are left out. Columns: total, Cl p, Cr d, Cu s, Cu d, Ga s, up, down.
-7.6: 0.18 0.04 0.00 0.00 0.00 0.04 0.09 0.09
-7.4: 0.31 0.07 0.00 0.00 0.00 0.07 0.15 0.16
-7.2: 0.01 0.00 0.00 0.00 0.00 0.00 0.01 0.01
-7.0: 0.02 0.01 0.00 0.00 0.00 0.00 0.02 0.00
-6.8: 0.21 0.06 0.01 0.01 0.00 0.00 0.18 0.03
-6.6: 0.44 0.13 0.01 0.02 0.01 0.00 0.24 0.19
-6.4: 0.46 0.14 0.01 0.02 0.01 0.00 0.22 0.24
-6.2: 0.49 0.15 0.01 0.01 0.01 0.00 0.21 0.28
-6.0: 0.62 0.19 0.01 0.01 0.01 0.00 0.34 0.29
-5.8: 1.02 0.32 0.01 0.00 0.02 0.00 0.53 0.49
-5.6: 0.99 0.32 0.02 0.00 0.02 0.00 0.51 0.48
-5.4: 0.95 0.31 0.02 0.00 0.03 0.00 0.48 0.47
-5.2: 0.96 0.32 0.03 0.00 0.03 0.00 0.50 0.46
-5.0: 1.10 0.37 0.03 0.00 0.04 0.00 0.56 0.54
-4.8: 1.09 0.38 0.03 0.00 0.04 0.00 0.53 0.56
-4.6: 1.14 0.41 0.03 0.00 0.04 0.00 0.58 0.56
-4.4: 1.20 0.44 0.02 0.00 0.04 0.00 0.59 0.61
-4.2: 1.44 0.54 0.02 0.00 0.05 0.00 0.71 0.73
-4.0: 1.31 0.50 0.02 0.00 0.04 0.00 0.62 0.69
-3.8: 1.26 0.50 0.01 0.00 0.03 0.00 0.62 0.64
-3.6: 1.20 0.49 0.01 0.00 0.02 0.00 0.59 0.61
-3.4: 0.89 0.38 0.01 0.00 0.01 0.00 0.40 0.50
-3.2: 0.21 0.09 0.00 0.00 0.00 0.00 0.07 0.14
-2.8: 0.02 0.00 0.00 0.00 0.00 0.00 0.01 0.01
-2.6: 0.34 0.08 0.00 0.00 0.02 0.04 0.18 0.16
-2.4: 0.14 0.03 0.00 0.00 0.01 0.02 0.06 0.08
-2.2: 0.01 0.00 0.01 0.00 0.00 0.00 0.01 0.00
-2.0: 0.19 0.01 0.12 0.00 0.02 0.00 0.19 0.00
-1.8: 0.30 0.01 0.21 0.00 0.03 0.00 0.30 0.00
-1.6: 0.51 0.01 0.17 0.00 0.26 0.00 0.40 0.11
-1.4: 0.97 0.02 0.22 0.00 0.62 0.00 0.61 0.36
-1.2: 1.55 0.05 0.23 0.00 1.10 0.00 0.90 0.64
-1.0: 1.56 0.08 0.15 0.00 1.11 0.00 0.79 0.77
-0.8: 1.21 0.07 0.11 0.00 0.86 0.00 0.66 0.55
-0.6: 0.22 0.01 0.02 0.00 0.15 0.00 0.15 0.07
-0.4: 0.02 0.00 0.01 0.00 0.00 0.00 0.02 0.00
-0.2: 0.28 0.03 0.18 0.00 0.02 0.00 0.28 0.00
0.0: 0.19 0.02 0.12 0.00 0.02 0.00 0.19 0.00
0.2: 0.01 0.00 0.00 0.00 0.00 0.00 0.01 0.00
0.8: 0.01 0.00 0.01 0.00 0.00 0.00 0.01 0.00
1.0: 0.20 0.02 0.14 0.00 0.00 0.00 0.20 0.00
1.2: 0.26 0.03 0.18 0.00 0.00 0.00 0.26 0.00
1.4: 0.03 0.00 0.02 0.00 0.00 0.00 0.03 0.00
2.0: 0.03 0.00 0.00 0.00 0.00 0.02 0.01 0.02
2.2: 0.22 0.03 0.01 0.00 0.00 0.16 0.09 0.13
2.4: 0.31 0.04 0.04 0.00 0.00 0.19 0.14 0.17
2.6: 0.22 0.01 0.12 0.00 0.00 0.02 0.01 0.22
2.8: 0.30 0.01 0.17 0.00 0.00 0.00 0.00 0.30
3.0: 0.52 0.02 0.24 0.01 0.00 0.00 0.08 0.44
3.2: 0.84 0.04 0.31 0.01 0.01 0.01 0.24 0.60
3.4: 0.71 0.04 0.26 0.01 0.00 0.00 0.17 0.54
3.6: 0.42 0.01 0.24 0.00 0.00 0.00 0.03 0.39
3.8: 0.26 0.01 0.11 0.01 0.00 0.02 0.06 0.19
4.0: 0.42 0.03 0.11 0.01 0.00 0.08 0.15 0.27
4.2: 0.36 0.03 0.09 0.01 0.00 0.07 0.12 0.24
4.4: 0.19 0.02 0.02 0.03 0.00 0.01 0.11 0.07
4.6: 0.27 0.02 0.01 0.04 0.00 0.01 0.14 0.12
4.8: 0.38 0.03 0.01 0.05 0.01 0.03 0.19 0.19
5.0: 0.29 0.02 0.01 0.02 0.00 0.02 0.19 0.10
5.2: 0.36 0.02 0.01 0.01 0.00 0.01 0.27 0.09
5.4: 0.44 0.02 0.01 0.01 0.01 0.01 0.25 0.20
5.6: 0.50 0.02 0.01 0.01 0.01 0.01 0.28 0.22
5.8: 0.60 0.03 0.01 0.01 0.01 0.01 0.30 0.30
6.0: 0.59 0.03 0.01 0.01 0.01 0.01 0.26 0.33
6.2: 0.58 0.03 0.01 0.01 0.01 0.03 0.26 0.32
6.4: 0.64 0.03 0.01 0.01 0.01 0.52 0.33 0.31
6.6: 0.62 0.03 0.01 0.01 0.01 0.52 0.31 0.31
6.8: 0.57 0.03 0.01 0.01 0.01 0.04 0.26 0.31
7.0: 0.62 0.04 0.01 0.01 0.01 0.16 0.35 0.26
7.2: 0.70 0.04 0.01 0.01 0.01 0.45 0.38 0.32
7.4: 0.77 0.05 0.01 0.01 0.01 0.50 0.42 0.35
7.6: 0.84 0.05 0.02 0.01 0.01 0.12 0.42 0.42
7.8: 0.85 0.06 0.02 0.01 0.01 0.17 0.41 0.44
8.0: 0.80 0.05 0.02 0.01 0.01 0.23 0.39 0.41
8.2: 0.82 0.05 0.02 0.00 0.01 0.14 0.41 0.41
8.4: 0.86 0.06 0.02 0.00 0.01 0.27 0.43 0.43
8.6: 0.91 0.06 0.02 0.00 0.01 0.32 0.46 0.45
8.8: 0.88 0.06 0.02 0.00 0.01 0.30 0.43 0.44

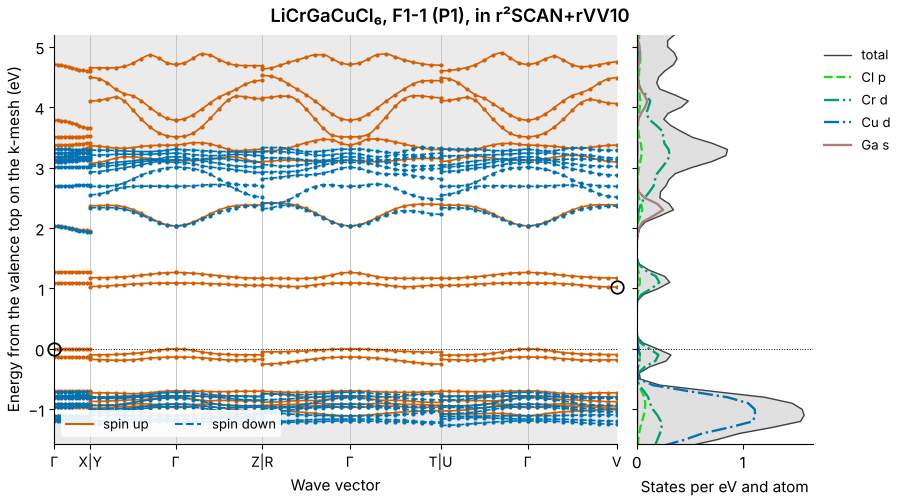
Bands and density of states of F1-1, in its cell of 20 atoms. The gap is 1.02 eV and indirect. The valence top lies at Γ with most weight on Cr d, and the conduction bottom at V with most on Cr d. Dots are calculated levels and lines join them in order of energy; only 16 bands round the valence top were kept for each spin, and any others lie in the grey areas. Rings mark the band edges.

F1-13, an ordering of polymorph F1, has 60 atoms in the cell that was calculated.
Relaxed:
P1; a 10.755, b 10.994, c 13.709, α 72.0, β 83.7, γ 61.1
Li 0.724 0.299 0.019
Li 0.046 0.973 0.015
Li 0.399 0.974 0.011
Li 0.712 0.638 0.015
Li 0.513 0.296 0.392
Li 0.056 0.643 0.019
Cr 0.844 0.333 0.246
Cr 0.840 0.003 0.251
Cr 0.513 0.003 0.244
Cr 0.503 0.672 0.247
Cr 0.174 0.672 0.248
Cr 0.169 0.339 0.251
Ga 0.397 0.744 0.661
Ga 0.380 0.692 0.844
Ga 0.061 0.414 0.658
Ga 0.042 0.366 0.840
Ga 0.732 0.080 0.658
Ga 0.716 0.031 0.841
Cu 0.346 0.332 0.014
Cu 0.180 0.967 0.382
Cu 0.051 0.779 0.553
Cu 0.844 0.634 0.381
Cu 0.716 0.450 0.548
Cu 0.381 0.115 0.547
Cl 0.051 0.859 0.364
Cl 0.490 0.785 0.907
Cl 0.630 0.132 0.139
Cl 0.054 0.209 0.357
Cl 0.748 0.191 0.358
Cl 0.945 0.134 0.134
Cl 0.159 0.790 0.902
Cl 0.179 0.891 0.576
Cl 0.826 0.885 0.600
Cl 0.639 0.468 0.133
Cl 0.825 0.787 0.918
Cl 0.849 0.206 0.589
Cl 0.715 0.528 0.361
Cl 0.147 0.468 0.899
Cl 0.287 0.805 0.138
Cl 0.721 0.876 0.358
Cl 0.411 0.863 0.354
Cl 0.609 0.801 0.132
Cl 0.823 0.455 0.902
Cl 0.842 0.561 0.575
Cl 0.493 0.550 0.602
Cl 0.313 0.143 0.126
Cl 0.482 0.447 0.924
Cl 0.514 0.870 0.595
Cl 0.380 0.192 0.363
Cl 0.825 0.123 0.905
Cl 0.957 0.467 0.138
Cl 0.385 0.548 0.358
Cl 0.078 0.526 0.359
Cl 0.273 0.472 0.137
Cl 0.496 0.125 0.896
Cl 0.510 0.222 0.578
Cl 0.158 0.218 0.602
Cl 0.971 0.803 0.134
Cl 0.159 0.123 0.919
Cl 0.183 0.536 0.593
Li has 4 or 6 Cl at 2.28–2.76 Å; Cr has 5 or 6 Cl at 2.36–2.84 Å (uncounted ones from 2.85); Ga has 3 Cl at 2.23–2.30 Å; Cu has 4 Cl at 2.23–2.54 Å.
By those neighbours, the Li polyhedra share edges with one another and form isolated groups and sheets; the Cr polyhedra share corners and edges with one another and form sheets; no two Ga share an anion; the Cu polyhedra share edges with one another and form isolated groups. All the bonds between cations and anions together form sheets.
Volume 22.46 Å³/atom. Energy +4.6 meV/atom above DFT's lowest, where the learned potential had +4.3 above its own lowest of these.
On the final k-mesh, 3×3×2, the largest force is 0.024 eV/Å.
The gap is 1.02 eV, and the smallest direct one 1.03 eV.
The valence top lies at k = (0.000, 0.000, 0.000) in the calculated cell's axes in the up spin, and is 59% Cr d, 26% Cu d and 14% Cl p. Its inverse masses along x, y and z are 0.09, 0.34 and 0.05 per electron mass.
The conduction bottom lies at k = (0.333, 0.333, 0.500) in the calculated cell's axes in the up spin, and is 84% Cr d and 12% Cl p. Its inverse masses along x, y and z are 0.11, 0.02 and 0.05 per electron mass.
The net moment's size is 24.00 μB for the 60 atoms, with Cr 3.41 in the atoms' spheres.
The relaxation and the bands in r²SCAN+rVV10 took 12504 s on 60 CPU cores (AMD EPYC), not counting earlier runs of it.

F1-138, an ordering of polymorph F1, has 60 atoms in the cell that was calculated.
Relaxed:
P1; a 10.740, b 11.043, c 13.944, α 104.0, β 95.9, γ 118.1
Li 0.318 0.696 0.015
Li 0.862 0.043 0.395
Li 0.524 0.372 0.392
Li 0.848 0.568 0.551
Li 0.641 0.028 0.021
Li 0.637 0.350 0.027
Cr 0.826 0.662 0.253
Cr 0.161 0.986 0.251
Cr 0.493 0.999 0.248
Cr 0.825 0.329 0.254
Cr 0.147 0.322 0.244
Cr 0.494 0.657 0.245
Ga 0.856 0.264 0.661
Ga 0.910 0.305 0.842
Ga 0.527 0.599 0.658
Ga 0.588 0.642 0.839
Ga 0.206 0.940 0.661
Ga 0.265 0.978 0.841
Cu 0.176 0.228 0.549
Cu 0.914 0.644 0.017
Cu 0.986 0.971 0.010
Cu 0.192 0.701 0.382
Cu 0.508 0.890 0.543
Cu 0.245 0.320 0.012
Cl 0.093 0.138 0.361
Cl 0.713 0.210 0.905
Cl 0.252 0.863 0.139
Cl 0.734 0.791 0.359
Cl 0.067 0.811 0.361
Cl 0.926 0.844 0.132
Cl 0.033 0.200 0.884
Cl 0.944 0.125 0.579
Cl 0.301 0.135 0.609
Cl 0.893 0.519 0.139
Cl 0.377 0.221 0.933
Cl 0.965 0.821 0.598
Cl 0.761 0.481 0.367
Cl 0.390 0.551 0.899
Cl 0.903 0.196 0.140
Cl 0.402 0.121 0.359
Cl 0.731 0.147 0.359
Cl 0.588 0.198 0.138
Cl 0.705 0.531 0.885
Cl 0.607 0.455 0.576
Cl 0.963 0.462 0.615
Cl 0.563 0.862 0.132
Cl 0.044 0.549 0.931
Cl 0.617 0.134 0.585
Cl 0.422 0.803 0.357
Cl 0.054 0.860 0.884
Cl 0.590 0.536 0.137
Cl 0.071 0.460 0.358
Cl 0.391 0.468 0.345
Cl 0.264 0.521 0.123
Cl 0.393 0.886 0.901
Cl 0.274 0.788 0.573
Cl 0.627 0.792 0.604
Cl 0.199 0.170 0.125
Cl 0.742 0.885 0.928
Cl 0.287 0.472 0.585
Li has 4 to 6 Cl at 2.28–2.81 Å; Cr has 5 or 6 Cl at 2.36–2.83 Å (uncounted ones from 2.91); Ga has 3 Cl at 2.23–2.30 Å; Cu has 4 Cl at 2.24–2.50 Å.
By those neighbours, the Li polyhedra share edges with one another and form isolated groups; the Cr polyhedra share corners and edges with one another and form sheets; no two Ga share an anion; the Cu polyhedra share corners and edges with one another and form isolated groups. All the bonds between cations and anions together form sheets.
Volume 22.82 Å³/atom. Energy +11.9 meV/atom above DFT's lowest, where the learned potential had +10.7 above its own lowest of these.
On the final k-mesh, 3×3×2, the largest force is 0.029 eV/Å.
The gap is 0.99 eV, and direct to within 0.005 eV.
The valence top lies at k = (0.000, 0.000, 0.000) in the calculated cell's axes in the up spin, and is 70% Cr d, 16% Cu d and 13% Cl p. Its inverse masses along x, y and z are 0.03, 0.14 and 0.01 per electron mass.
The conduction bottom lies at k = (0.333, 0.000, 0.500) in the calculated cell's axes in the up spin, and is 84% Cr d and 12% Cl p. Its inverse masses along x, y and z are 0.13, 0.01 and 0.05 per electron mass.
The net moment's size is 24.00 μB for the 60 atoms, with Cr 3.40 to 3.42 in the atoms' spheres.
The relaxation and the bands in r²SCAN+rVV10 took 6649 s on 60 CPU cores (Intel(R) Xeon(R) Processor), not counting earlier runs of it.

F1-65, an ordering of polymorph F1, has 60 atoms in the cell that was calculated.
Relaxed:
P1; a 10.756, b 10.967, c 13.800, α 102.9, β 96.1, γ 118.0
Li 0.310 0.693 0.023
Li 0.863 0.039 0.394
Li 0.984 0.031 0.015
Li 0.646 0.350 0.015
Li 0.196 0.705 0.391
Li 0.298 0.357 0.017
Cr 0.823 0.660 0.247
Cr 0.165 0.994 0.247
Cr 0.495 0.999 0.251
Cr 0.828 0.321 0.247
Cr 0.161 0.332 0.248
Cr 0.495 0.661 0.250
Ga 0.863 0.263 0.661
Ga 0.921 0.310 0.844
Ga 0.523 0.592 0.660
Ga 0.579 0.639 0.843
Ga 0.188 0.922 0.656
Ga 0.246 0.967 0.838
Cu 0.175 0.222 0.542
Cu 0.928 0.664 0.015
Cu 0.525 0.369 0.385
Cu 0.834 0.554 0.547
Cu 0.591 0.991 0.013
Cu 0.509 0.893 0.550
Cl 0.095 0.140 0.360
Cl 0.720 0.208 0.900
Cl 0.259 0.871 0.138
Cl 0.736 0.787 0.357
Cl 0.062 0.807 0.352
Cl 0.934 0.859 0.126
Cl 0.050 0.216 0.901
Cl 0.944 0.119 0.579
Cl 0.292 0.119 0.602
Cl 0.890 0.519 0.134
Cl 0.387 0.210 0.919
Cl 0.949 0.798 0.583
Cl 0.755 0.469 0.359
Cl 0.381 0.544 0.906
Cl 0.921 0.197 0.139
Cl 0.405 0.127 0.359
Cl 0.732 0.145 0.359
Cl 0.598 0.187 0.126
Cl 0.703 0.536 0.894
Cl 0.603 0.448 0.578
Cl 0.959 0.457 0.605
Cl 0.563 0.856 0.138
Cl 0.046 0.556 0.928
Cl 0.623 0.138 0.594
Cl 0.432 0.812 0.366
Cl 0.048 0.877 0.900
Cl 0.580 0.527 0.137
Cl 0.068 0.454 0.358
Cl 0.399 0.478 0.359
Cl 0.261 0.533 0.137
Cl 0.369 0.864 0.890
Cl 0.274 0.781 0.576
Cl 0.627 0.788 0.607
Cl 0.232 0.196 0.132
Cl 0.711 0.883 0.928
Cl 0.283 0.467 0.590
Li has 4 or 6 Cl at 2.28–2.81 Å; Cr has 5 or 6 Cl at 2.36–2.87 Å (uncounted ones from 2.88); Ga has 3 Cl at 2.23–2.30 Å; Cu has 4 Cl at 2.23–2.52 Å.
By those neighbours, the Li polyhedra share edges with one another and form isolated groups; the Cr polyhedra share corners and edges with one another and form sheets; no two Ga share an anion; the Cu polyhedra share edges with one another and form isolated groups. All the bonds between cations and anions together form sheets.
Volume 22.63 Å³/atom. Energy +8.8 meV/atom above DFT's lowest, where the learned potential had +7.9 above its own lowest of these.
On the final k-mesh, 3×3×2, the largest force is 0.018 eV/Å.
The gap is 1.00 eV, and the smallest direct one 1.01 eV.
The valence top lies at k = (0.000, 0.000, 0.000) in the calculated cell's axes in the up spin, and is 63% Cr d, 22% Cu d and 13% Cl p. Its inverse masses along x, y and z are 0.09, 0.34 and 0.02 per electron mass.
The conduction bottom lies at k = (0.333, 0.000, 0.500) in the calculated cell's axes in the up spin, and is 84% Cr d and 11% Cl p. Its inverse masses along x, y and z are 0.14, 0.01 and 0.05 per electron mass.
The net moment's size is 24.00 μB for the 60 atoms, with Cr 3.40 to 3.42 in the atoms' spheres.
The relaxation and the bands in r²SCAN+rVV10 took 23788 s on 60 CPU cores (Intel(R) Xeon(R) Processor), not counting earlier runs of it.

S10, an ordered state of polymorph S5, has 20 atoms in the cell that was calculated.
Its relaxation, from the learned potential's structure, with the volume in Å³/atom, the pressure in GPa, the largest force in eV/Å and the energy in meV/atom above the last step's:
22.665 -0.17 0.358 +3.07
22.214 +0.28 0.355 +3.04
22.374 +0.15 0.040 +0.91
22.382 +0.05 0.030 +0.66
22.326 +0.08 0.135 +0.66
22.401 -0.03 0.088 +0.58
22.352 +0.05 0.028 +0.42
22.291 +0.12 0.104 +0.43
22.277 +0.14 0.069 +0.25
22.291 +0.12 0.055 +0.08
22.386 -0.01 0.113 +0.36
22.320 +0.05 0.025 +0.06
22.308 +0.08 0.011 0.00
Relaxed:
P1; a 6.179, b 6.273, c 13.063, α 88.3, β 87.6, γ 61.9
Li 0.013 0.702 0.989
Li 0.670 0.354 0.991
Cr 0.712 0.013 0.758
Cr 0.379 0.683 0.761
Ga 0.272 0.005 0.346
Ga 0.317 0.034 0.164
Cu 0.084 0.333 0.617
Cu 0.609 0.321 0.464
Cl 0.086 0.682 0.648
Cl 0.351 0.391 0.872
Cl 0.676 0.708 0.867
Cl 0.729 0.314 0.637
Cl 0.425 0.976 0.653
Cl 0.001 0.360 0.093
Cl 0.987 0.038 0.872
Cl 0.593 0.679 0.410
Cl 0.933 0.984 0.396
Cl 0.664 0.030 0.102
Cl 0.331 0.699 0.096
Cl 0.242 0.326 0.436
Li has 6 Cl at 2.46–2.72 Å; Cr has 6 Cl at 2.37–2.80 Å; Ga has 3 Cl at 2.24–2.29 Å; Cu has 4 Cl at 2.25–2.51 Å.
By those neighbours, the Li polyhedra share edges with one another and form sheets; the Cr polyhedra share edges with one another and form sheets; no two Ga share an anion; the Cu polyhedra share corners with one another and form chains. All the bonds between cations and anions together form sheets.

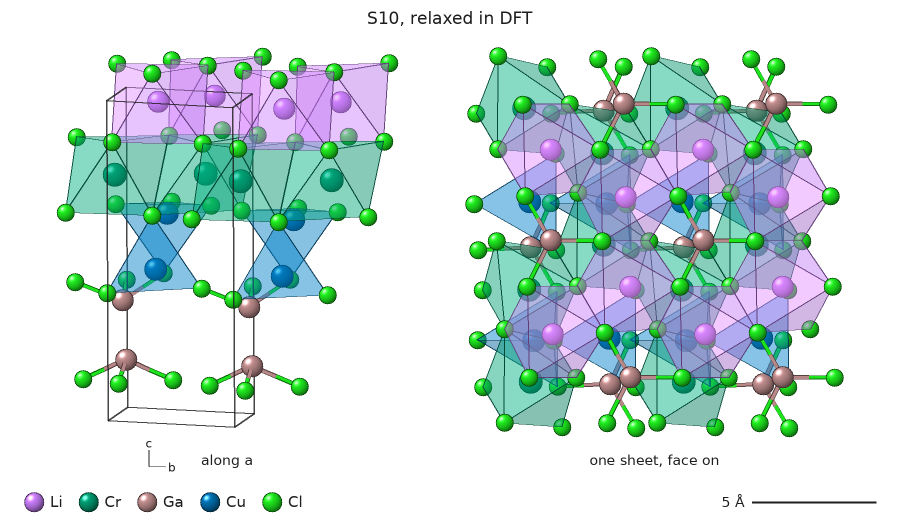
S10, relaxed in DFT, seen along a (left) and as one sheet, face on (right), with its conventional cell outlined. Polyhedra are drawn round Li, Cr and Cu.

Volume 22.31 Å³/atom. Energy +2.0 meV/atom above DFT's lowest, where the learned potential had +1.6 above its own lowest of these.
On the final k-mesh, 4×4×2, the largest force is 0.010 eV/Å.
The gap is 1.01 eV, and the smallest direct one 1.03 eV.
The valence top lies at Γ in the up spin, and is 68% Cr d, 16% Cu d and 15% Cl p. Its inverse masses along x, y and z are 0.14, 0.54 and 0.03 per electron mass.
The conduction bottom lies at Z in the up spin, and is 84% Cr d and 12% Cl p. Its inverse masses along x, y and z are 0.36, 0.04 and 0.00 per electron mass.
The net moment's size is 8.00 μB for the 20 atoms, with Cr 3.41 in the atoms' spheres.
The relaxation and the bands in r²SCAN+rVV10 took 10181 s on 16 CPU cores (Intel(R) Xeon(R) Processor).
The bands nearest the valence top, in eV from it, for the up spin:
Γ: -1.03 -0.97 -0.92 -0.72 -0.64 -0.59 -0.13 0.00 1.07 1.28 2.06 3.12 3.56 3.73 3.94 4.69
X: -1.03 -0.97 -0.92 -0.72 -0.64 -0.58 -0.13 0.00 1.05 1.28 1.99 3.36 3.57 3.75 3.76 4.63
Y: -1.03 -1.00 -0.86 -0.74 -0.73 -0.57 -0.20 -0.07 1.05 1.19 2.40 3.26 3.46 4.08 4.43 4.58
Z: -0.98 -0.90 -0.87 -0.83 -0.75 -0.69 -0.20 -0.09 1.01 1.19 2.45 3.16 3.58 4.01 4.39 4.75
R: -1.03 -0.90 -0.86 -0.78 -0.72 -0.65 -0.29 -0.02 1.04 1.19 2.43 3.31 3.40 4.15 4.34 4.85
T: -1.03 -0.90 -0.86 -0.78 -0.72 -0.64 -0.29 -0.03 1.04 1.19 2.47 3.30 3.38 4.14 4.38 4.86
U: -0.98 -0.92 -0.87 -0.83 -0.75 -0.69 -0.21 -0.07 1.01 1.19 2.41 3.19 3.59 4.06 4.32 4.76
V: -1.02 -1.00 -0.87 -0.75 -0.73 -0.57 -0.19 -0.08 1.04 1.19 2.43 3.24 3.48 4.06 4.42 4.69
0.5 of the way from Γ to X: -1.03 -0.97 -0.92 -0.72 -0.64 -0.59 -0.13 0.00 1.06 1.28 2.02 3.23 3.56 3.74 3.87 4.67
0.5 of the way from Y to Γ: -1.02 -0.98 -0.88 -0.77 -0.68 -0.58 -0.20 -0.07 1.06 1.23 2.32 3.30 3.46 4.00 4.25 4.86
0.5 of the way from Γ to Z: -1.02 -0.94 -0.87 -0.77 -0.70 -0.64 -0.20 -0.06 1.05 1.22 2.36 3.24 3.56 3.98 4.26 4.89
0.5 of the way from R to Γ: -1.00 -0.96 -0.85 -0.78 -0.69 -0.62 -0.21 -0.01 1.02 1.18 2.34 3.27 3.60 4.02 4.29 4.88
0.5 of the way from Γ to T: -1.00 -0.96 -0.86 -0.78 -0.69 -0.62 -0.21 -0.01 1.02 1.19 2.35 3.25 3.58 3.97 4.31 4.91
0.5 of the way from U to Γ: -1.02 -0.95 -0.87 -0.77 -0.71 -0.64 -0.20 -0.06 1.04 1.22 2.34 3.27 3.61 3.96 4.28 4.81
0.5 of the way from Γ to V: -1.01 -0.97 -0.87 -0.77 -0.68 -0.58 -0.20 -0.06 1.06 1.23 2.31 3.33 3.44 3.98 4.25 4.89
The bands nearest the valence top, in eV from it, for the down spin:
Γ: -1.30 -1.12 -1.04 -0.97 -0.89 -0.71 -0.67 -0.59 2.05 2.73 3.02 3.08 3.13 3.19 3.25 3.29
X: -1.30 -1.12 -1.04 -0.97 -0.89 -0.71 -0.66 -0.58 1.96 2.73 3.03 3.10 3.14 3.19 3.29 3.32
Y: -1.30 -1.13 -1.05 -1.03 -0.97 -0.81 -0.73 -0.62 2.38 2.51 2.72 2.93 3.02 3.16 3.24 3.30
Z: -1.25 -1.17 -1.04 -0.97 -0.92 -0.83 -0.81 -0.73 2.38 2.51 2.69 2.93 3.00 3.14 3.25 3.28
R: -1.21 -1.19 -1.04 -1.01 -0.93 -0.83 -0.80 -0.65 2.27 2.50 2.81 3.01 3.06 3.12 3.30 3.40
T: -1.21 -1.19 -1.04 -1.01 -0.94 -0.83 -0.80 -0.65 2.30 2.45 2.81 2.97 3.06 3.16 3.28 3.35
U: -1.25 -1.17 -1.04 -0.97 -0.92 -0.83 -0.81 -0.73 2.42 2.51 2.68 2.91 3.01 3.15 3.24 3.26
V: -1.30 -1.13 -1.05 -1.02 -0.97 -0.81 -0.73 -0.63 2.39 2.50 2.69 2.90 3.02 3.14 3.24 3.33
0.5 of the way from Γ to X: -1.30 -1.12 -1.04 -0.97 -0.89 -0.71 -0.66 -0.58 2.00 2.73 3.03 3.09 3.14 3.19 3.29 3.31
0.5 of the way from Y to Γ: -1.29 -1.08 -1.07 -1.01 -0.96 -0.79 -0.70 -0.61 2.27 2.73 2.81 3.00 3.06 3.16 3.25 3.35
0.5 of the way from Γ to Z: -1.26 -1.14 -1.05 -0.99 -0.94 -0.77 -0.74 -0.66 2.31 2.69 2.79 3.02 3.06 3.14 3.24 3.33
0.5 of the way from R to Γ: -1.26 -1.14 -1.06 -0.98 -0.95 -0.78 -0.73 -0.64 2.30 2.63 2.90 2.96 3.08 3.20 3.25 3.33
0.5 of the way from Γ to T: -1.26 -1.15 -1.05 -0.98 -0.95 -0.78 -0.74 -0.64 2.31 2.62 2.90 2.96 3.08 3.19 3.24 3.28
0.5 of the way from U to Γ: -1.26 -1.14 -1.05 -0.99 -0.94 -0.77 -0.74 -0.65 2.30 2.71 2.78 3.01 3.06 3.15 3.22 3.35
0.5 of the way from Γ to V: -1.29 -1.09 -1.07 -1.00 -0.96 -0.79 -0.70 -0.60 2.27 2.71 2.82 3.01 3.06 3.15 3.27 3.36
The density of states per eV and atom, smeared by 0.1 eV, against the energy in eV from the valence top. An orbital's share counts only what lies in the atoms' spheres. Energies with no states are left out. Columns: total, Cl p, Cr d, Cu d, Ga s, up, down.
-7.6: 0.07 0.02 0.00 0.00 0.02 0.04 0.03
-7.4: 0.38 0.09 0.00 0.00 0.08 0.19 0.19
-7.2: 0.05 0.01 0.00 0.00 0.01 0.03 0.03
-7.0: 0.04 0.01 0.00 0.00 0.00 0.04 0.00
-6.8: 0.23 0.07 0.01 0.00 0.00 0.18 0.04
-6.6: 0.41 0.12 0.01 0.01 0.00 0.23 0.18
-6.4: 0.42 0.13 0.01 0.01 0.00 0.19 0.23
-6.2: 0.51 0.15 0.01 0.01 0.00 0.23 0.28
-6.0: 0.57 0.18 0.01 0.01 0.00 0.30 0.27
-5.8: 0.94 0.30 0.01 0.01 0.00 0.49 0.44
-5.6: 1.06 0.34 0.02 0.02 0.00 0.54 0.52
-5.4: 0.98 0.32 0.02 0.03 0.00 0.51 0.47
-5.2: 1.02 0.34 0.03 0.04 0.00 0.51 0.51
-5.0: 1.00 0.34 0.03 0.04 0.00 0.52 0.48
-4.8: 1.08 0.38 0.03 0.04 0.00 0.53 0.56
-4.6: 1.09 0.39 0.03 0.03 0.00 0.56 0.53
-4.4: 1.12 0.40 0.02 0.03 0.00 0.55 0.57
-4.2: 1.17 0.44 0.02 0.03 0.00 0.58 0.60
-4.0: 1.33 0.51 0.02 0.04 0.00 0.63 0.70
-3.8: 1.32 0.52 0.02 0.03 0.00 0.66 0.66
-3.6: 1.39 0.56 0.01 0.03 0.00 0.67 0.72
-3.4: 1.03 0.43 0.01 0.02 0.00 0.47 0.56
-3.2: 0.30 0.13 0.00 0.00 0.00 0.10 0.19
-3.0: 0.01 0.01 0.00 0.00 0.00 0.00 0.01
-2.6: 0.14 0.03 0.00 0.01 0.02 0.08 0.06
-2.4: 0.33 0.08 0.00 0.02 0.04 0.16 0.17
-2.2: 0.03 0.01 0.00 0.00 0.00 0.01 0.01
-2.0: 0.17 0.01 0.11 0.01 0.00 0.17 0.00
-1.8: 0.30 0.01 0.21 0.03 0.00 0.30 0.00
-1.6: 0.38 0.01 0.18 0.13 0.00 0.34 0.04
-1.4: 1.11 0.02 0.21 0.76 0.00 0.66 0.44
-1.2: 1.31 0.04 0.21 0.91 0.00 0.78 0.53
-1.0: 1.40 0.06 0.17 0.99 0.00 0.74 0.66
-0.8: 1.17 0.07 0.10 0.84 0.00 0.63 0.54
-0.6: 0.62 0.04 0.04 0.45 0.00 0.35 0.28
-0.4: 0.07 0.01 0.02 0.03 0.00 0.06 0.01
-0.2: 0.26 0.02 0.16 0.03 0.00 0.26 0.00
0.0: 0.20 0.02 0.13 0.02 0.00 0.20 0.00
0.2: 0.01 0.00 0.01 0.00 0.00 0.01 0.00
0.8: 0.01 0.00 0.01 0.00 0.00 0.01 0.00
1.0: 0.20 0.02 0.14 0.00 0.00 0.20 0.00
1.2: 0.25 0.02 0.17 0.00 0.00 0.25 0.00
1.4: 0.04 0.00 0.02 0.00 0.00 0.04 0.00
2.0: 0.03 0.00 0.00 0.00 0.02 0.01 0.01
2.2: 0.16 0.02 0.01 0.00 0.11 0.06 0.10
2.4: 0.36 0.05 0.04 0.01 0.23 0.16 0.20
2.6: 0.23 0.01 0.12 0.00 0.03 0.02 0.21
2.8: 0.29 0.01 0.17 0.00 0.00 0.00 0.29
3.0: 0.41 0.01 0.24 0.00 0.00 0.01 0.40
3.2: 0.70 0.03 0.31 0.00 0.01 0.16 0.54
3.4: 0.69 0.04 0.24 0.00 0.01 0.20 0.50
3.6: 0.61 0.03 0.24 0.00 0.00 0.13 0.48
3.8: 0.30 0.01 0.13 0.00 0.01 0.05 0.25
4.0: 0.36 0.03 0.09 0.00 0.06 0.15 0.21
4.2: 0.47 0.04 0.10 0.00 0.10 0.18 0.29
4.4: 0.24 0.02 0.02 0.00 0.03 0.12 0.12
4.6: 0.18 0.01 0.02 0.00 0.01 0.07 0.12
4.8: 0.27 0.02 0.01 0.00 0.01 0.18 0.09
5.0: 0.40 0.03 0.01 0.00 0.03 0.22 0.18
5.2: 0.37 0.02 0.01 0.00 0.02 0.26 0.12
5.4: 0.47 0.03 0.01 0.01 0.01 0.27 0.19
5.6: 0.53 0.03 0.01 0.01 0.02 0.28 0.26
5.8: 0.56 0.03 0.01 0.01 0.02 0.29 0.27
6.0: 0.61 0.03 0.01 0.01 0.02 0.30 0.31
6.2: 0.58 0.03 0.01 0.01 0.02 0.26 0.31
6.4: 0.64 0.04 0.01 0.01 0.02 0.31 0.33
6.6: 0.64 0.04 0.01 0.01 0.02 0.29 0.34

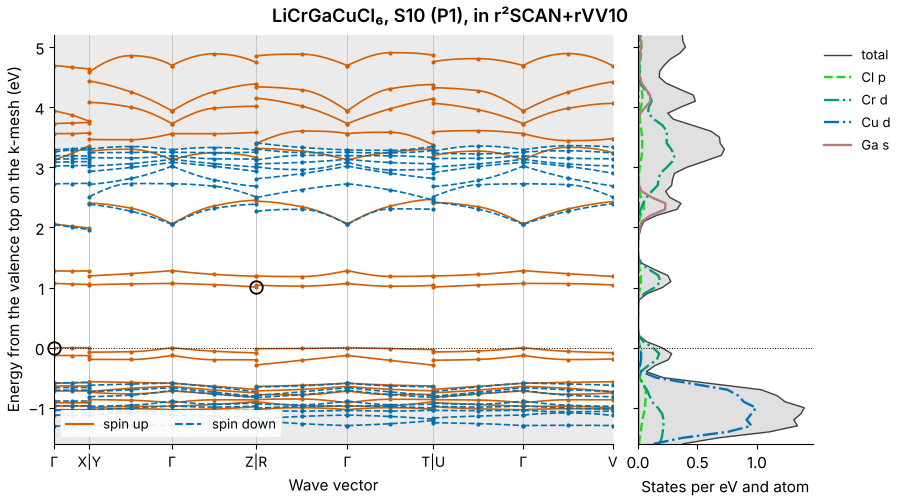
Bands and density of states of S10, in its cell of 20 atoms. The gap is 1.01 eV and indirect. The valence top lies at Γ with most weight on Cr d, and the conduction bottom at Z with most on Cr d. Dots are calculated levels and lines join them in order of energy; only 16 bands round the valence top were kept for each spin, and any others lie in the grey areas. Rings mark the band edges.

S107, an ordered state of polymorph S12, has 20 atoms in the cell that was calculated.
Its relaxation, from the learned potential's structure, with the volume in Å³/atom, the pressure in GPa, the largest force in eV/Å and the energy in meV/atom above the last step's:
22.443 -0.18 0.338 +6.43
21.997 +0.36 0.339 +6.39
22.123 +0.23 0.218 +4.43
22.306 +0.04 0.159 +4.57
22.254 +0.05 0.073 +3.79
22.178 +0.17 0.151 +3.32
22.064 +0.66 0.841 +4.76
22.160 +0.22 0.124 +1.98
22.151 +0.59 0.564 +2.92
22.242 +0.14 0.287 +1.14
22.513 +0.01 0.311 +2.69
22.338 +0.01 0.129 +0.19
22.330 +0.12 0.084 +0.04
22.359 +0.11 0.062 +0.02
22.367 +0.08 0.015 0.00
Relaxed:
P1; a 6.202, b 6.301, c 13.147, α 87.6, β 88.7, γ 60.6
Li 0.643 0.586 0.967
Li 0.984 0.932 0.962
Cr 0.670 0.282 0.736
Cr 0.007 0.621 0.735
Ga 0.229 0.291 0.317
Ga 0.302 0.253 0.137
Cu 0.366 0.957 0.587
Cu 0.887 0.968 0.435
Cl 0.706 0.594 0.631
Cl 0.681 0.935 0.833
Cl 0.304 0.627 0.846
Cl 0.340 0.318 0.634
Cl 0.517 0.974 0.416
Cl 0.313 0.924 0.069
Cl 0.959 0.278 0.851
Cl 0.222 0.625 0.373
Cl 0.869 0.318 0.366
Cl 0.976 0.590 0.066
Cl 0.643 0.252 0.075
Cl 0.001 0.962 0.603
Li has 6 Cl at 2.48–2.86 Å; Cr has 6 Cl at 2.36–2.73 Å; Ga has 3 Cl at 2.23–2.30 Å; Cu has 4 Cl at 2.25–2.43 Å.
By those neighbours, the Li polyhedra share edges with one another and form sheets; the Cr polyhedra share edges with one another and form sheets; no two Ga share an anion; the Cu polyhedra share corners with one another and form chains. All the bonds between cations and anions together form sheets.

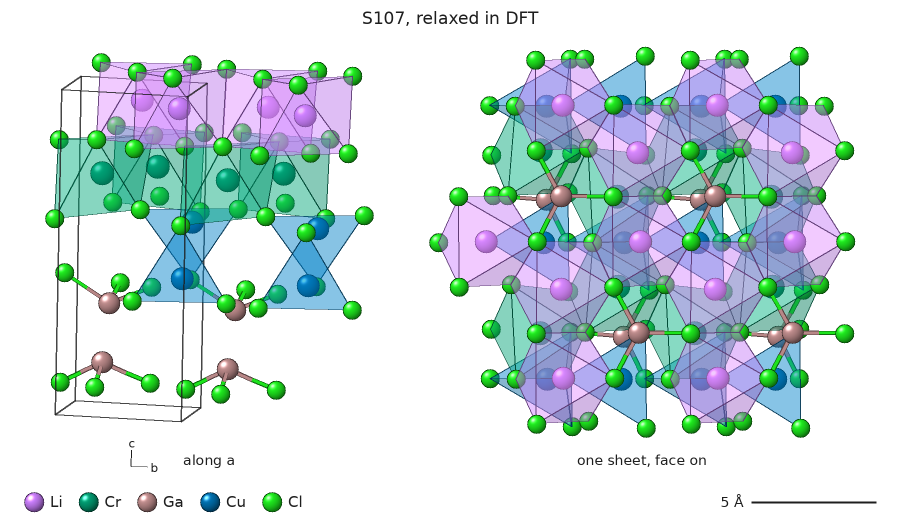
S107, relaxed in DFT, seen along a (left) and as one sheet, face on (right), with its conventional cell outlined. Polyhedra are drawn round Li, Cr and Cu.

Volume 22.37 Å³/atom. Energy +1.9 meV/atom above DFT's lowest, where the learned potential had +5.7 above its own lowest of these.
On the final k-mesh, 4×4×2, the largest force is 0.015 eV/Å.
The gap is 0.89 eV, and the smallest direct one 0.93 eV.
The valence top lies at Γ in the up spin, and is 67% Cr d, 18% Cu d and 14% Cl p. Its inverse masses along x, y and z are 0.25, 0.28 and 0.01 per electron mass.
The conduction bottom lies at k = (0.500, 0.250, 0.500) in the calculated cell's axes in the up spin, and is 84% Cr d and 10% Cl p. Its inverse masses along x, y and z are 0.21, 0.28 and 0.10 per electron mass.
The net moment's size is 8.00 μB for the 20 atoms, with Cr 3.42 in the atoms' spheres.
The relaxation and the bands in r²SCAN+rVV10 took 11868 s on 16 CPU cores (AMD EPYC).
The bands nearest the valence top, in eV from it, for the up spin:
Γ: -1.04 -1.00 -0.99 -0.73 -0.68 -0.55 -0.12 0.00 0.95 1.08 1.98 3.05 3.51 3.58 3.92 4.63
X: -1.01 -0.92 -0.87 -0.84 -0.73 -0.68 -0.21 -0.13 0.94 0.98 2.36 3.22 3.29 4.03 4.41 4.86
Y: -1.05 -1.00 -0.99 -0.73 -0.68 -0.54 -0.13 0.00 0.94 1.07 1.91 3.27 3.54 3.61 3.73 4.57
Z: -1.05 -1.02 -0.92 -0.79 -0.78 -0.54 -0.22 -0.04 0.98 0.99 2.30 3.24 3.35 4.04 4.38 4.54
R: -1.02 -0.96 -0.89 -0.81 -0.76 -0.72 -0.19 -0.14 0.94 0.98 2.33 3.16 3.42 4.05 4.33 4.71
T: -1.05 -1.02 -0.92 -0.80 -0.78 -0.54 -0.22 -0.04 0.97 0.99 2.32 3.23 3.36 4.01 4.35 4.58
U: -1.01 -0.95 -0.89 -0.80 -0.76 -0.72 -0.20 -0.14 0.93 0.98 2.35 3.16 3.41 3.98 4.39 4.68
V: -1.02 -0.92 -0.87 -0.84 -0.73 -0.69 -0.20 -0.10 0.95 0.98 2.32 3.26 3.29 4.01 4.42 4.79
0.5 of the way from Γ to X: -1.02 -0.99 -0.92 -0.80 -0.70 -0.61 -0.18 -0.06 0.94 0.99 2.26 3.19 3.43 3.89 4.24 4.90
0.5 of the way from Y to Γ: -1.04 -1.00 -0.99 -0.73 -0.68 -0.54 -0.12 0.00 0.95 1.07 1.94 3.15 3.52 3.59 3.85 4.60
0.5 of the way from Γ to Z: -1.05 -1.01 -0.95 -0.79 -0.71 -0.54 -0.22 -0.03 0.92 1.07 2.23 3.19 3.40 3.93 4.21 4.82
0.5 of the way from R to Γ: -1.03 -0.99 -0.93 -0.77 -0.73 -0.61 -0.17 -0.08 0.94 0.99 2.24 3.19 3.50 3.91 4.23 4.84
0.5 of the way from Γ to T: -1.05 -1.01 -0.95 -0.80 -0.72 -0.54 -0.21 -0.02 0.92 1.07 2.21 3.28 3.38 3.85 4.18 4.80
0.5 of the way from U to Γ: -1.03 -0.99 -0.93 -0.78 -0.73 -0.61 -0.17 -0.08 0.94 0.99 2.26 3.17 3.47 3.92 4.20 4.86
0.5 of the way from Γ to V: -1.02 -0.99 -0.92 -0.80 -0.71 -0.61 -0.18 -0.05 0.93 0.98 2.25 3.21 3.46 3.94 4.22 4.89
The bands nearest the valence top, in eV from it, for the down spin:
Γ: -1.36 -1.13 -1.05 -0.99 -0.95 -0.69 -0.65 -0.56 1.98 2.73 2.78 2.88 3.03 3.10 3.17 3.24
X: -1.23 -1.22 -1.05 -1.05 -0.95 -0.82 -0.75 -0.67 2.29 2.33 2.68 2.79 2.92 3.02 3.19 3.24
Y: -1.36 -1.12 -1.05 -0.99 -0.95 -0.69 -0.65 -0.55 1.89 2.73 2.78 2.88 3.02 3.16 3.21 3.23
Z: -1.36 -1.14 -1.08 -1.05 -1.02 -0.80 -0.71 -0.58 2.26 2.37 2.67 2.73 2.88 3.18 3.20 3.28
R: -1.27 -1.19 -1.06 -1.03 -0.94 -0.79 -0.77 -0.71 2.32 2.36 2.66 2.80 2.93 3.02 3.15 3.21
T: -1.36 -1.14 -1.08 -1.05 -1.02 -0.80 -0.71 -0.58 2.28 2.35 2.64 2.71 2.89 3.14 3.20 3.28
U: -1.27 -1.19 -1.06 -1.03 -0.94 -0.79 -0.77 -0.71 2.24 2.41 2.66 2.81 2.91 2.98 3.21 3.27
V: -1.23 -1.21 -1.06 -1.05 -0.94 -0.82 -0.75 -0.67 2.22 2.42 2.69 2.81 2.93 2.98 3.19 3.27
0.5 of the way from Γ to X: -1.31 -1.15 -1.06 -1.02 -0.98 -0.77 -0.70 -0.61 2.23 2.55 2.72 2.79 3.00 3.04 3.16 3.24
0.5 of the way from Y to Γ: -1.36 -1.12 -1.05 -0.99 -0.95 -0.69 -0.65 -0.55 1.93 2.73 2.78 2.88 3.02 3.15 3.18 3.23
0.5 of the way from Γ to Z: -1.36 -1.11 -1.07 -1.04 -1.00 -0.77 -0.68 -0.57 2.18 2.64 2.71 2.77 2.94 3.11 3.19 3.24
0.5 of the way from R to Γ: -1.31 -1.15 -1.07 -1.02 -0.97 -0.75 -0.72 -0.62 2.21 2.60 2.71 2.80 2.98 3.04 3.18 3.28
0.5 of the way from Γ to T: -1.36 -1.11 -1.07 -1.03 -1.00 -0.77 -0.68 -0.56 2.17 2.65 2.72 2.77 2.92 3.12 3.21 3.28
0.5 of the way from U to Γ: -1.31 -1.15 -1.07 -1.02 -0.97 -0.75 -0.72 -0.62 2.20 2.62 2.70 2.80 3.00 3.03 3.16 3.27
0.5 of the way from Γ to V: -1.31 -1.15 -1.06 -1.02 -0.98 -0.77 -0.70 -0.61 2.20 2.56 2.72 2.78 3.00 3.04 3.21 3.25
The density of states per eV and atom, smeared by 0.1 eV, against the energy in eV from the valence top. An orbital's share counts only what lies in the atoms' spheres. Energies with no states are left out. Columns: total, Cl p, Cr d, Cu d, Ga s, up, down.
-7.6: 0.22 0.05 0.00 0.00 0.05 0.11 0.11
-7.4: 0.26 0.06 0.00 0.00 0.06 0.13 0.13
-7.2: 0.01 0.00 0.00 0.00 0.00 0.00 0.00
-7.0: 0.04 0.01 0.00 0.00 0.00 0.04 0.00
-6.8: 0.24 0.07 0.01 0.00 0.00 0.19 0.06
-6.6: 0.43 0.13 0.01 0.01 0.00 0.25 0.18
-6.4: 0.50 0.15 0.01 0.01 0.00 0.23 0.26
-6.2: 0.59 0.18 0.01 0.01 0.00 0.27 0.32
-6.0: 0.70 0.22 0.01 0.01 0.00 0.38 0.32
-5.8: 1.02 0.32 0.02 0.02 0.00 0.53 0.49
-5.6: 0.98 0.32 0.02 0.02 0.00 0.49 0.50
-5.4: 1.01 0.33 0.02 0.03 0.00 0.53 0.48
-5.2: 1.02 0.34 0.03 0.04 0.00 0.52 0.50
-5.0: 1.10 0.38 0.04 0.05 0.00 0.58 0.52
-4.8: 1.18 0.41 0.03 0.04 0.00 0.55 0.62
-4.6: 1.11 0.40 0.02 0.03 0.00 0.54 0.56
-4.4: 1.08 0.40 0.02 0.03 0.00 0.52 0.55
-4.2: 1.19 0.45 0.02 0.04 0.00 0.58 0.60
-4.0: 1.26 0.49 0.01 0.04 0.00 0.61 0.65
-3.8: 1.35 0.54 0.01 0.03 0.00 0.67 0.68
-3.6: 1.26 0.52 0.01 0.02 0.00 0.63 0.63
-3.4: 0.78 0.33 0.01 0.01 0.00 0.34 0.44
-3.2: 0.16 0.07 0.00 0.00 0.00 0.04 0.12
-2.8: 0.02 0.01 0.00 0.00 0.00 0.01 0.01
-2.6: 0.34 0.08 0.00 0.02 0.04 0.18 0.16
-2.4: 0.13 0.03 0.00 0.01 0.02 0.06 0.08
-2.2: 0.07 0.00 0.05 0.01 0.00 0.07 0.00
-2.0: 0.30 0.01 0.21 0.02 0.00 0.30 0.00
-1.8: 0.15 0.01 0.10 0.02 0.00 0.15 0.00
-1.6: 0.50 0.01 0.20 0.22 0.00 0.42 0.08
-1.4: 1.30 0.03 0.27 0.86 0.00 0.79 0.51
-1.2: 1.20 0.04 0.21 0.82 0.00 0.71 0.49
-1.0: 1.30 0.06 0.10 0.98 0.00 0.68 0.62
-0.8: 1.01 0.06 0.07 0.75 0.00 0.57 0.44
-0.6: 0.61 0.04 0.03 0.46 0.00 0.28 0.33
-0.4: 0.08 0.01 0.02 0.04 0.00 0.06 0.02
-0.2: 0.29 0.03 0.18 0.03 0.00 0.29 0.00
0.0: 0.18 0.02 0.11 0.02 0.00 0.18 0.00
0.2: 0.01 0.00 0.00 0.00 0.00 0.01 0.00
0.8: 0.10 0.01 0.07 0.00 0.00 0.10 0.00
1.0: 0.35 0.03 0.24 0.01 0.00 0.35 0.00
1.2: 0.05 0.01 0.03 0.00 0.00 0.05 0.00
1.8: 0.01 0.00 0.00 0.00 0.01 0.00 0.01
2.0: 0.05 0.01 0.00 0.00 0.03 0.02 0.03
2.2: 0.32 0.05 0.02 0.00 0.23 0.14 0.18
2.4: 0.27 0.03 0.08 0.00 0.11 0.09 0.19
2.6: 0.34 0.01 0.21 0.00 0.01 0.00 0.34
2.8: 0.32 0.01 0.20 0.00 0.00 0.00 0.32
3.0: 0.41 0.02 0.23 0.00 0.00 0.03 0.38
3.2: 0.72 0.04 0.24 0.00 0.01 0.23 0.50
3.4: 0.78 0.04 0.28 0.00 0.01 0.20 0.58
3.6: 0.31 0.01 0.13 0.00 0.00 0.05 0.26
3.8: 0.34 0.02 0.15 0.00 0.01 0.06 0.27
4.0: 0.50 0.03 0.14 0.00 0.09 0.17 0.33
4.2: 0.30 0.03 0.03 0.00 0.07 0.15 0.15
4.4: 0.19 0.02 0.02 0.00 0.02 0.10 0.09
4.6: 0.20 0.02 0.02 0.00 0.01 0.09 0.11
4.8: 0.34 0.03 0.01 0.00 0.02 0.20 0.14
5.0: 0.40 0.03 0.01 0.00 0.02 0.25 0.16
5.2: 0.35 0.02 0.00 0.00 0.01 0.23 0.12
5.4: 0.52 0.03 0.01 0.01 0.01 0.28 0.23
5.6: 0.55 0.03 0.01 0.01 0.02 0.27 0.28
5.8: 0.60 0.03 0.01 0.01 0.02 0.31 0.29
6.0: 0.58 0.03 0.01 0.01 0.02 0.30 0.28
6.2: 0.60 0.03 0.01 0.01 0.02 0.27 0.34
6.4: 0.63 0.04 0.01 0.01 0.02 0.29 0.34

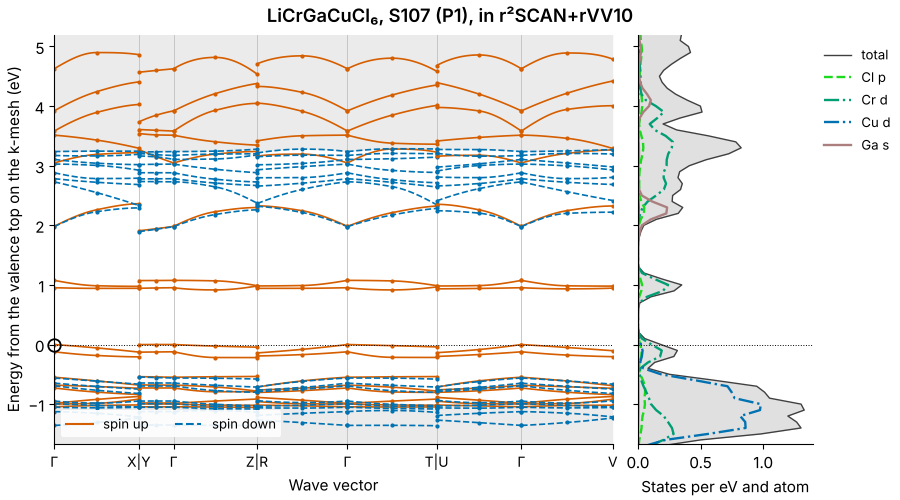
Bands and density of states of S107, in its cell of 20 atoms. The gap is 0.89 eV and indirect. The valence top lies at Γ with most weight on Cr d, and the conduction bottom at k = (0.50, 0.25, 0.50) in the calculated cell's axes with most on Cr d. Dots are calculated levels and lines join them in order of energy; only 16 bands round the valence top were kept for each spin, and any others lie in the grey areas. A ring marks the valence top.

S11, an ordered state, has 20 atoms in the cell that was calculated.
Its relaxation, from the learned potential's structure, with the volume in Å³/atom, the pressure in GPa, the largest force in eV/Å and the energy in meV/atom above the last step's:
22.519 -0.21 0.340 +2.19
22.072 +0.34 0.337 +2.21
22.287 +0.13 0.133 +0.34
22.292 +0.13 0.119 +0.46
22.330 +0.03 0.037 +0.04
22.304 +0.08 0.035 +0.03
22.312 +0.14 0.009 0.00
22.374 +0.01 0.013 +0.01
22.346 +0.07 0.005 0.00
Relaxed:
P1; a 6.202, b 6.294, c 13.504, α 100.9, β 91.5, γ 119.3
Li 0.088 0.541 0.994
Li 0.771 0.892 0.998
Cr 0.994 0.079 0.767
Cr 0.317 0.739 0.765
Ga 0.626 0.475 0.348
Ga 0.491 0.309 0.169
Cu 0.585 0.329 0.619
Cu 0.005 0.227 0.465
Cl 0.620 0.715 0.664
Cl 0.353 0.474 0.865
Cl 0.737 0.140 0.883
Cl 0.260 0.991 0.664
Cl 0.948 0.331 0.634
Cl 0.784 0.595 0.093
Cl 0.047 0.792 0.878
Cl 0.651 0.846 0.401
Cl 0.002 0.537 0.399
Cl 0.131 0.275 0.108
Cl 0.462 0.937 0.105
Cl 0.371 0.224 0.448
Li has 6 Cl at 2.46–2.86 Å; Cr has 6 Cl at 2.37–2.74 Å; Ga has 3 Cl at 2.23–2.30 Å; Cu has 4 Cl at 2.25–2.44 Å.
By those neighbours, the Li polyhedra share edges with one another and form sheets; the Cr polyhedra share edges with one another and form sheets; no two Ga share an anion; the Cu polyhedra share corners with one another and form chains. All the bonds between cations and anions together form sheets.

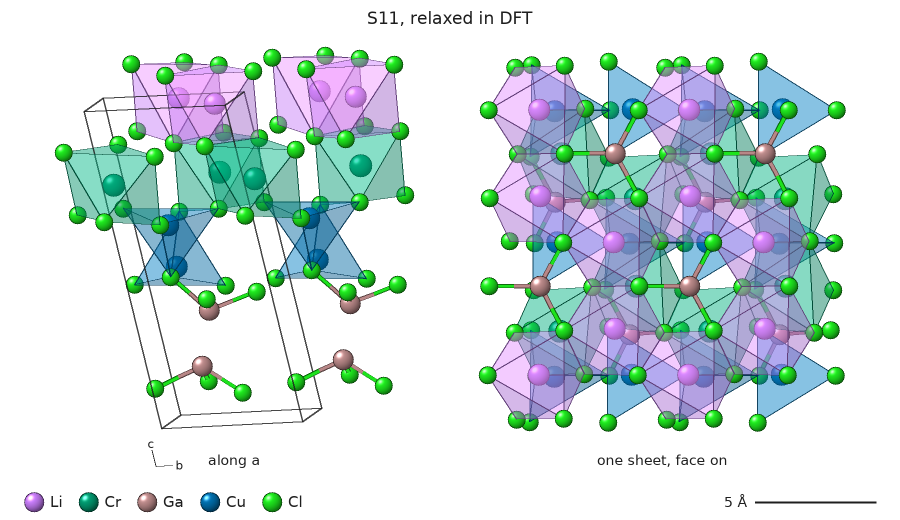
S11, relaxed in DFT, seen along a (left) and as one sheet, face on (right), with its conventional cell outlined. Polyhedra are drawn round Li, Cr and Cu.

Volume 22.35 Å³/atom. Energy +1.7 meV/atom above DFT's lowest, where the learned potential had +1.8 above its own lowest of these.
On the final k-mesh, 5×5×2, the largest force is 0.006 eV/Å.
The gap is 0.89 eV, and the smallest direct one 0.94 eV.
The valence top lies at Γ in the up spin, and is 68% Cr d, 18% Cu d and 14% Cl p. Its inverse masses along x, y and z are 0.26, 0.21 and 0.01 per electron mass.
The conduction bottom lies at k = (-0.400, 0.200, 0.500) in the calculated cell's axes in the up spin, and is 84% Cr d and 10% Cl p. Its inverse masses along x, y and z are 0.39, 0.28 and 0.04 per electron mass.
The net moment's size is 8.00 μB for the 20 atoms, with Cr 3.42 in the atoms' spheres.
The relaxation and the bands in r²SCAN+rVV10 took 11179 s on 16 CPU cores (Intel(R) Xeon(R) Processor).
The bands nearest the valence top, in eV from it, for the up spin:
Γ: -1.06 -1.02 -0.99 -0.74 -0.70 -0.56 -0.13 0.00 0.95 1.07 1.98 3.03 3.49 3.61 3.91 4.64
X: -1.03 -0.96 -0.86 -0.81 -0.77 -0.73 -0.21 -0.12 0.94 0.97 2.32 3.14 3.43 4.01 4.29 4.66
Y: -1.06 -1.02 -0.99 -0.74 -0.69 -0.55 -0.14 0.00 0.95 1.07 1.89 3.24 3.52 3.58 3.71 4.55
Z: -1.06 -1.03 -0.92 -0.81 -0.79 -0.55 -0.23 -0.04 0.96 0.98 2.32 3.20 3.35 3.98 4.40 4.57
R: -1.01 -0.92 -0.90 -0.87 -0.74 -0.71 -0.20 -0.13 0.94 0.98 2.31 3.21 3.30 4.03 4.41 4.81
T: -1.06 -1.03 -0.92 -0.81 -0.79 -0.55 -0.22 -0.05 0.97 0.99 2.28 3.18 3.37 4.03 4.34 4.55
U: -1.02 -0.93 -0.90 -0.87 -0.74 -0.70 -0.19 -0.14 0.93 0.98 2.35 3.23 3.27 4.01 4.42 4.75
V: -1.04 -0.96 -0.86 -0.81 -0.77 -0.73 -0.21 -0.12 0.94 0.99 2.33 3.11 3.42 3.95 4.34 4.68
0.5 of the way from Γ to X: -1.04 -1.01 -0.92 -0.79 -0.75 -0.62 -0.18 -0.06 0.93 0.99 2.26 3.17 3.48 3.92 4.22 4.81
0.5 of the way from Y to Γ: -1.06 -1.02 -0.99 -0.74 -0.69 -0.56 -0.13 0.00 0.95 1.07 1.93 3.13 3.49 3.59 3.83 4.59
0.5 of the way from Γ to Z: -1.06 -1.03 -0.95 -0.81 -0.73 -0.55 -0.22 -0.03 0.92 1.07 2.20 3.17 3.34 3.93 4.21 4.74
0.5 of the way from R to Γ: -1.03 -1.00 -0.95 -0.81 -0.72 -0.62 -0.17 -0.08 0.94 0.99 2.23 3.17 3.45 3.90 4.21 4.84
0.5 of the way from Γ to T: -1.06 -1.03 -0.95 -0.81 -0.73 -0.55 -0.22 -0.03 0.91 1.07 2.21 3.22 3.36 3.90 4.19 4.78
0.5 of the way from U to Γ: -1.03 -1.00 -0.95 -0.81 -0.72 -0.62 -0.17 -0.08 0.94 0.99 2.22 3.13 3.46 3.90 4.20 4.90
0.5 of the way from Γ to V: -1.04 -1.01 -0.92 -0.79 -0.74 -0.62 -0.19 -0.06 0.94 0.99 2.25 3.18 3.44 3.90 4.22 4.86
The bands nearest the valence top, in eV from it, for the down spin:
Γ: -1.36 -1.14 -1.06 -1.00 -0.96 -0.71 -0.66 -0.58 1.97 2.73 2.77 2.87 3.02 3.07 3.17 3.24
X: -1.28 -1.20 -1.07 -1.06 -0.95 -0.80 -0.78 -0.73 2.27 2.33 2.68 2.80 2.93 2.97 3.16 3.23
Y: -1.36 -1.14 -1.06 -1.00 -0.96 -0.71 -0.66 -0.56 1.89 2.73 2.78 2.88 3.03 3.14 3.19 3.23
Z: -1.37 -1.15 -1.09 -1.06 -1.04 -0.82 -0.73 -0.60 2.27 2.34 2.66 2.73 2.88 3.13 3.21 3.28
R: -1.25 -1.23 -1.07 -1.04 -0.95 -0.84 -0.76 -0.69 2.24 2.43 2.65 2.80 2.91 2.98 3.19 3.23
T: -1.37 -1.15 -1.09 -1.06 -1.04 -0.82 -0.73 -0.59 2.25 2.36 2.64 2.71 2.88 3.12 3.20 3.27
U: -1.25 -1.23 -1.07 -1.04 -0.95 -0.84 -0.76 -0.69 2.31 2.35 2.65 2.80 2.93 2.98 3.15 3.27
V: -1.28 -1.20 -1.07 -1.06 -0.94 -0.80 -0.78 -0.73 2.20 2.38 2.68 2.78 2.93 3.01 3.17 3.25
0.5 of the way from Γ to X: -1.32 -1.17 -1.07 -1.04 -0.99 -0.76 -0.73 -0.64 2.23 2.56 2.72 2.78 2.99 3.03 3.15 3.25
0.5 of the way from Y to Γ: -1.36 -1.14 -1.06 -1.00 -0.96 -0.71 -0.66 -0.57 1.93 2.73 2.78 2.88 3.02 3.12 3.17 3.23
0.5 of the way from Γ to Z: -1.37 -1.12 -1.08 -1.04 -1.02 -0.79 -0.70 -0.58 2.16 2.64 2.71 2.77 2.94 3.12 3.19 3.23
0.5 of the way from R to Γ: -1.32 -1.17 -1.07 -1.03 -0.99 -0.78 -0.71 -0.63 2.18 2.62 2.70 2.79 3.00 3.04 3.17 3.26
0.5 of the way from Γ to T: -1.37 -1.12 -1.08 -1.04 -1.02 -0.79 -0.70 -0.58 2.16 2.65 2.70 2.77 2.94 3.11 3.20 3.24
0.5 of the way from U to Γ: -1.32 -1.17 -1.07 -1.03 -0.99 -0.78 -0.71 -0.63 2.19 2.59 2.69 2.80 3.01 3.04 3.18 3.23
0.5 of the way from Γ to V: -1.32 -1.17 -1.07 -1.04 -0.99 -0.76 -0.73 -0.64 2.20 2.57 2.73 2.77 2.98 3.05 3.15 3.27
The density of states per eV and atom, smeared by 0.1 eV, against the energy in eV from the valence top. An orbital's share counts only what lies in the atoms' spheres. Energies with no states are left out. Columns: total, Cl p, Cr d, Cu d, Ga s, up, down.
-7.8: 0.01 0.00 0.00 0.00 0.00 0.00 0.00
-7.6: 0.26 0.06 0.00 0.00 0.06 0.13 0.13
-7.4: 0.23 0.05 0.00 0.00 0.05 0.11 0.12
-7.2: 0.01 0.00 0.00 0.00 0.00 0.00 0.00
-7.0: 0.05 0.01 0.00 0.00 0.00 0.05 0.00
-6.8: 0.26 0.08 0.01 0.00 0.00 0.20 0.07
-6.6: 0.42 0.12 0.01 0.00 0.00 0.24 0.18
-6.4: 0.51 0.15 0.01 0.01 0.00 0.24 0.26
-6.2: 0.59 0.18 0.01 0.01 0.00 0.26 0.33
-6.0: 0.74 0.23 0.01 0.01 0.00 0.41 0.33
-5.8: 1.03 0.33 0.02 0.02 0.00 0.53 0.50
-5.6: 0.98 0.32 0.02 0.02 0.00 0.49 0.49
-5.4: 1.00 0.33 0.02 0.03 0.00 0.52 0.48
-5.2: 1.02 0.34 0.03 0.04 0.00 0.52 0.50
-5.0: 1.12 0.39 0.04 0.05 0.00 0.58 0.54
-4.8: 1.15 0.41 0.03 0.04 0.00 0.54 0.62
-4.6: 1.11 0.40 0.02 0.03 0.00 0.55 0.56
-4.4: 1.09 0.40 0.02 0.03 0.00 0.53 0.56
-4.2: 1.18 0.45 0.02 0.04 0.00 0.58 0.60
-4.0: 1.30 0.50 0.01 0.04 0.00 0.63 0.67
-3.8: 1.29 0.51 0.01 0.03 0.00 0.63 0.65
-3.6: 1.33 0.55 0.01 0.02 0.00 0.67 0.66
-3.4: 0.72 0.30 0.01 0.01 0.00 0.29 0.43
-3.2: 0.11 0.05 0.00 0.00 0.00 0.02 0.08
-2.8: 0.03 0.01 0.00 0.00 0.00 0.02 0.01
-2.6: 0.36 0.09 0.00 0.02 0.05 0.19 0.18
-2.4: 0.10 0.03 0.00 0.01 0.01 0.04 0.06
-2.2: 0.07 0.00 0.05 0.01 0.00 0.07 0.00
-2.0: 0.31 0.01 0.21 0.02 0.00 0.31 0.00
-1.8: 0.15 0.01 0.10 0.02 0.00 0.15 0.00
-1.6: 0.54 0.01 0.21 0.25 0.00 0.44 0.10
-1.4: 1.32 0.03 0.27 0.88 0.00 0.79 0.53
-1.2: 1.21 0.04 0.20 0.83 0.00 0.70 0.51
-1.0: 1.28 0.06 0.10 0.96 0.00 0.67 0.60
-0.8: 1.03 0.06 0.07 0.76 0.00 0.57 0.46
-0.6: 0.55 0.04 0.02 0.41 0.00 0.26 0.29
-0.4: 0.07 0.01 0.02 0.03 0.00 0.05 0.02
-0.2: 0.29 0.03 0.18 0.03 0.00 0.29 0.00
0.0: 0.18 0.02 0.11 0.02 0.00 0.18 0.00
0.2: 0.01 0.00 0.00 0.00 0.00 0.01 0.00
0.8: 0.11 0.01 0.07 0.00 0.00 0.11 0.00
1.0: 0.35 0.03 0.24 0.01 0.00 0.35 0.00
1.2: 0.05 0.00 0.03 0.00 0.00 0.05 0.00
1.8: 0.01 0.00 0.00 0.00 0.00 0.00 0.00
2.0: 0.07 0.01 0.00 0.00 0.05 0.03 0.04
2.2: 0.32 0.05 0.02 0.00 0.22 0.14 0.18
2.4: 0.26 0.02 0.08 0.00 0.10 0.08 0.19
2.6: 0.35 0.01 0.21 0.00 0.01 0.00 0.35
2.8: 0.32 0.01 0.20 0.00 0.00 0.00 0.32
3.0: 0.44 0.02 0.23 0.00 0.00 0.05 0.39
3.2: 0.74 0.04 0.25 0.00 0.01 0.23 0.51
3.4: 0.75 0.04 0.27 0.00 0.00 0.19 0.56
3.6: 0.29 0.01 0.13 0.00 0.00 0.06 0.24
3.8: 0.35 0.02 0.16 0.00 0.02 0.07 0.29
4.0: 0.49 0.03 0.14 0.00 0.09 0.15 0.33
4.2: 0.32 0.03 0.03 0.00 0.07 0.17 0.15
4.4: 0.16 0.01 0.02 0.00 0.01 0.08 0.08
4.6: 0.23 0.02 0.02 0.00 0.01 0.10 0.13
4.8: 0.36 0.03 0.01 0.00 0.02 0.21 0.15
5.0: 0.37 0.03 0.01 0.00 0.02 0.24 0.13
5.2: 0.38 0.02 0.00 0.01 0.01 0.24 0.14
5.4: 0.48 0.02 0.01 0.01 0.01 0.27 0.21
5.6: 0.59 0.03 0.01 0.01 0.02 0.31 0.29
5.8: 0.54 0.03 0.01 0.01 0.02 0.27 0.28
6.0: 0.64 0.04 0.01 0.01 0.02 0.32 0.32
6.2: 0.62 0.04 0.01 0.01 0.02 0.31 0.31
6.4: 0.62 0.04 0.01 0.01 0.02 0.27 0.35
6.6: 0.56 0.03 0.01 0.01 0.01 0.27 0.29

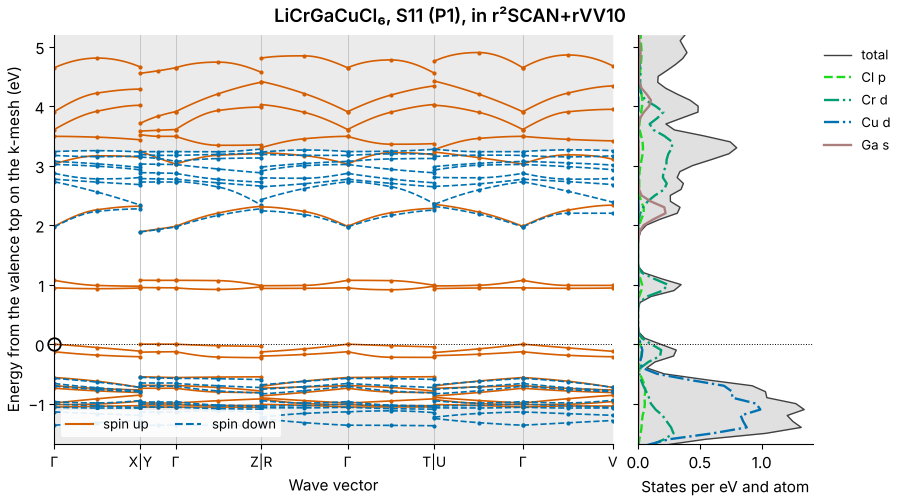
Bands and density of states of S11, in its cell of 20 atoms. The gap is 0.89 eV and indirect. The valence top lies at Γ with most weight on Cr d, and the conduction bottom at k = (-0.40, 0.20, 0.50) in the calculated cell's axes with most on Cr d. Dots are calculated levels and lines join them in order of energy; only 16 bands round the valence top were kept for each spin, and any others lie in the grey areas. A ring marks the valence top.

S113, an ordered state of polymorph S13, has 20 atoms in the cell that was calculated.
Relaxed:
P1; a 6.221, b 6.224, c 13.444, α 90.7, β 102.5, γ 117.8
Li 0.129 0.598 0.956
Li 0.778 0.910 0.958
Cr 0.936 0.149 0.727
Cr 0.607 0.489 0.729
Ga 0.645 0.341 0.315
Ga 0.561 0.317 0.132
Cu 0.161 0.734 0.593
Cu 0.044 0.050 0.420
Cl 0.385 0.557 0.840
Cl 0.532 0.749 0.615
Cl 0.028 0.892 0.841
Cl 0.822 0.402 0.618
Cl 0.658 0.017 0.380
Cl 0.186 0.299 0.066
Cl 0.726 0.236 0.840
Cl 0.020 0.672 0.398
Cl 0.358 0.377 0.380
Cl 0.856 0.626 0.072
Cl 0.519 0.963 0.062
Cl 0.167 0.102 0.613
Li has 6 Cl at 2.47–2.68 Å; Cr has 6 Cl at 2.37–2.83 Å; Ga has 3 Cl at 2.24–2.29 Å; Cu has 4 Cl at 2.23–2.54 Å.
By those neighbours, the Li polyhedra share edges with one another and form sheets; the Cr polyhedra share edges with one another and form sheets; no two Ga share an anion; the Cu polyhedra share edges with one another and form isolated groups. All the bonds between cations and anions together form sheets.
Volume 22.27 Å³/atom. Energy +5.8 meV/atom above DFT's lowest, where the learned potential had +5.8 above its own lowest of these.
On the final k-mesh, 4×5×2, the largest force is 0.022 eV/Å.
The gap is 1.00 eV, and direct to within 0.005 eV.
The valence top lies at Γ in the up spin, and is 63% Cr d, 20% Cu d and 16% Cl p. Its inverse masses along x, y and z are 0.16, 0.50 and 0.00 per electron mass.
The conduction bottom lies at V in the up spin, and is 83% Cr d and 12% Cl p. Its inverse masses along x, y and z are 0.25, 0.03 and 0.08 per electron mass.
The net moment's size is 8.00 μB for the 20 atoms, with Cr 3.41 in the atoms' spheres.
The relaxation and the bands in r²SCAN+rVV10 took 6229 s on 16 CPU cores (AMD EPYC).

S12, an ordered state, has 20 atoms in the cell that was calculated.
Its relaxation, from the learned potential's structure, with the volume in Å³/atom, the pressure in GPa, the largest force in eV/Å and the energy in meV/atom above the last step's:
22.508 -0.20 0.341 +2.16
22.061 +0.34 0.339 +2.28
22.275 +0.17 0.125 +0.29
22.297 +0.12 0.121 +0.42
22.334 0.00 0.042 +0.05
22.282 +0.10 0.032 +0.03
22.296 +0.10 0.011 0.00
Relaxed:
P1; a 6.197, b 6.295, c 13.131, α 87.6, β 88.6, γ 60.6
Li 0.303 0.682 0.017
Li 0.965 0.337 0.020
Cr 0.277 0.987 0.247
Cr 0.939 0.648 0.248
Ga 0.718 0.977 0.666
Ga 0.645 0.017 0.846
Cu 0.582 0.311 0.395
Cu 0.060 0.299 0.549
Cl 0.241 0.674 0.352
Cl 0.266 0.333 0.150
Cl 0.643 0.641 0.137
Cl 0.946 0.306 0.380
Cl 0.607 0.949 0.349
Cl 0.633 0.345 0.914
Cl 0.988 0.991 0.131
Cl 0.725 0.642 0.611
Cl 0.079 0.949 0.618
Cl 0.303 0.017 0.908
Cl 0.972 0.679 0.916
Cl 0.431 0.294 0.566
Li has 6 Cl at 2.48–2.84 Å; Cr has 6 Cl at 2.36–2.73 Å; Ga has 3 Cl at 2.23–2.29 Å; Cu has 4 Cl at 2.25–2.43 Å.
By those neighbours, the Li polyhedra share edges with one another and form sheets; the Cr polyhedra share edges with one another and form sheets; no two Ga share an anion; the Cu polyhedra share corners with one another and form chains. All the bonds between cations and anions together form sheets.

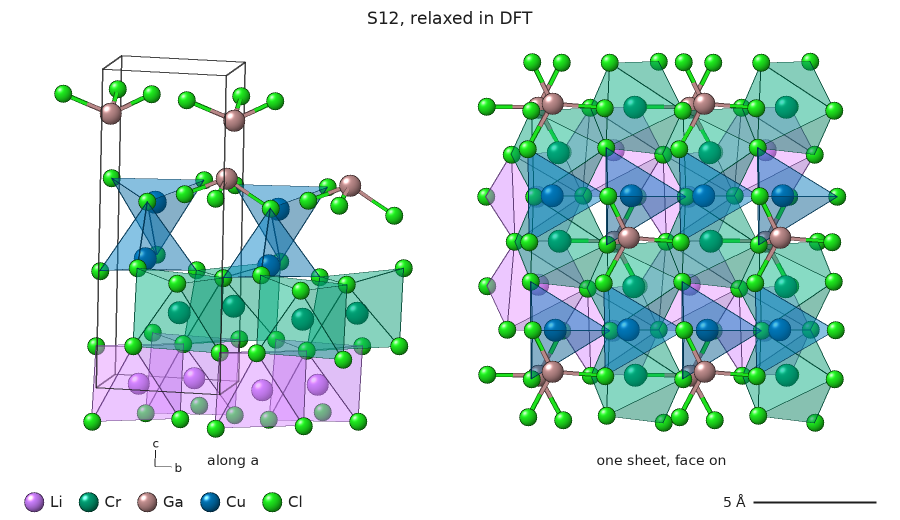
S12, relaxed in DFT, seen along a (left) and as one sheet, face on (right), with its conventional cell outlined. Polyhedra are drawn round Li, Cr and Cu.

Volume 22.30 Å³/atom. Energy +1.8 meV/atom above DFT's lowest, where the learned potential had +2.0 above its own lowest of these.
On the final k-mesh, 4×4×2, the largest force is 0.011 eV/Å.
The gap is 0.89 eV, and the smallest direct one 0.93 eV.
The valence top lies at Γ in the up spin, and is 67% Cr d, 18% Cu d and 14% Cl p. Its inverse masses along x, y and z are 0.26, 0.28 and 0.01 per electron mass.
The conduction bottom lies at k = (0.500, 0.250, 0.500) in the calculated cell's axes in the up spin, and is 84% Cr d and 10% Cl p. Its inverse masses along x, y and z are 0.21, 0.28 and 0.10 per electron mass.
The net moment's size is 8.00 μB for the 20 atoms, with Cr 3.42 in the atoms' spheres.
The relaxation and the bands in r²SCAN+rVV10 took 6182 s on 16 CPU cores (AMD EPYC).
The bands nearest the valence top, in eV from it, for the up spin:
Γ: -1.05 -1.00 -0.99 -0.73 -0.69 -0.56 -0.12 0.00 0.95 1.08 1.99 3.05 3.52 3.58 3.92 4.63
X: -1.02 -0.92 -0.88 -0.84 -0.74 -0.69 -0.21 -0.12 0.94 0.98 2.37 3.22 3.30 4.02 4.41 4.86
Y: -1.05 -1.00 -0.99 -0.73 -0.68 -0.55 -0.13 0.00 0.94 1.07 1.92 3.27 3.54 3.61 3.73 4.57
Z: -1.06 -1.03 -0.92 -0.80 -0.79 -0.54 -0.22 -0.04 0.98 0.98 2.30 3.24 3.35 4.04 4.38 4.54
R: -1.02 -0.96 -0.89 -0.81 -0.77 -0.72 -0.19 -0.14 0.94 0.98 2.33 3.17 3.42 4.04 4.33 4.71
T: -1.05 -1.02 -0.92 -0.81 -0.79 -0.55 -0.22 -0.04 0.97 0.99 2.33 3.23 3.37 4.00 4.36 4.58
U: -1.02 -0.95 -0.89 -0.81 -0.77 -0.72 -0.20 -0.13 0.93 0.98 2.36 3.16 3.41 3.97 4.39 4.69
V: -1.02 -0.92 -0.88 -0.84 -0.74 -0.70 -0.20 -0.10 0.94 0.98 2.33 3.27 3.29 4.00 4.42 4.79
0.5 of the way from Γ to X: -1.03 -0.99 -0.93 -0.80 -0.71 -0.62 -0.18 -0.06 0.94 0.99 2.27 3.19 3.43 3.90 4.24 4.89
0.5 of the way from Y to Γ: -1.05 -1.00 -0.99 -0.73 -0.69 -0.55 -0.13 0.00 0.95 1.07 1.95 3.15 3.52 3.60 3.84 4.60
0.5 of the way from Γ to Z: -1.05 -1.02 -0.95 -0.80 -0.72 -0.55 -0.22 -0.03 0.92 1.07 2.23 3.20 3.40 3.93 4.21 4.81
0.5 of the way from R to Γ: -1.03 -1.00 -0.94 -0.78 -0.74 -0.62 -0.17 -0.08 0.94 0.99 2.25 3.19 3.51 3.92 4.23 4.84
0.5 of the way from Γ to T: -1.05 -1.02 -0.95 -0.80 -0.72 -0.55 -0.22 -0.02 0.92 1.07 2.22 3.28 3.38 3.85 4.18 4.80
0.5 of the way from U to Γ: -1.03 -1.00 -0.94 -0.78 -0.74 -0.62 -0.17 -0.08 0.94 0.99 2.27 3.17 3.48 3.92 4.20 4.85
0.5 of the way from Γ to V: -1.03 -0.99 -0.92 -0.81 -0.71 -0.62 -0.18 -0.05 0.93 0.98 2.25 3.21 3.46 3.95 4.21 4.88
The bands nearest the valence top, in eV from it, for the down spin:
Γ: -1.36 -1.13 -1.06 -1.00 -0.95 -0.70 -0.66 -0.57 1.98 2.73 2.78 2.88 3.03 3.10 3.17 3.23
X: -1.24 -1.22 -1.06 -1.05 -0.95 -0.83 -0.76 -0.67 2.29 2.33 2.68 2.78 2.92 3.02 3.19 3.25
Y: -1.36 -1.13 -1.06 -1.00 -0.95 -0.70 -0.66 -0.55 1.90 2.73 2.77 2.88 3.02 3.16 3.20 3.23
Z: -1.37 -1.14 -1.09 -1.05 -1.03 -0.81 -0.72 -0.59 2.26 2.37 2.66 2.72 2.88 3.18 3.20 3.27
R: -1.27 -1.20 -1.07 -1.04 -0.95 -0.80 -0.77 -0.72 2.32 2.36 2.65 2.79 2.93 3.01 3.15 3.21
T: -1.37 -1.15 -1.09 -1.05 -1.03 -0.81 -0.72 -0.59 2.29 2.34 2.64 2.71 2.88 3.14 3.20 3.28
U: -1.27 -1.20 -1.07 -1.04 -0.94 -0.80 -0.77 -0.72 2.24 2.41 2.65 2.81 2.91 2.98 3.21 3.27
V: -1.24 -1.22 -1.06 -1.05 -0.95 -0.83 -0.75 -0.67 2.22 2.41 2.68 2.80 2.92 2.98 3.19 3.27
0.5 of the way from Γ to X: -1.32 -1.16 -1.07 -1.03 -0.99 -0.77 -0.71 -0.62 2.23 2.54 2.72 2.78 3.00 3.04 3.16 3.24
0.5 of the way from Y to Γ: -1.36 -1.13 -1.06 -1.00 -0.95 -0.70 -0.66 -0.56 1.94 2.73 2.77 2.88 3.02 3.14 3.18 3.23
0.5 of the way from Γ to Z: -1.36 -1.12 -1.08 -1.04 -1.01 -0.78 -0.69 -0.57 2.19 2.64 2.70 2.77 2.94 3.11 3.19 3.24
0.5 of the way from R to Γ: -1.32 -1.16 -1.07 -1.02 -0.98 -0.76 -0.73 -0.62 2.22 2.60 2.70 2.80 2.98 3.04 3.17 3.27
0.5 of the way from Γ to T: -1.36 -1.12 -1.08 -1.04 -1.01 -0.78 -0.69 -0.57 2.18 2.64 2.72 2.76 2.92 3.11 3.20 3.28
0.5 of the way from U to Γ: -1.32 -1.16 -1.07 -1.02 -0.98 -0.76 -0.73 -0.63 2.21 2.61 2.70 2.80 3.00 3.03 3.16 3.27
0.5 of the way from Γ to V: -1.32 -1.16 -1.07 -1.02 -0.99 -0.77 -0.71 -0.62 2.21 2.56 2.72 2.78 2.99 3.04 3.20 3.25
The density of states per eV and atom, smeared by 0.1 eV, against the energy in eV from the valence top. An orbital's share counts only what lies in the atoms' spheres. Energies with no states are left out. Columns: total, Cl p, Cr d, Cu d, Ga s, up, down.
-7.8: 0.01 0.00 0.00 0.00 0.00 0.00 0.00
-7.6: 0.24 0.06 0.00 0.00 0.05 0.12 0.12
-7.4: 0.25 0.06 0.00 0.00 0.05 0.12 0.13
-7.2: 0.01 0.00 0.00 0.00 0.00 0.00 0.00
-7.0: 0.05 0.01 0.00 0.00 0.00 0.05 0.00
-6.8: 0.26 0.07 0.01 0.00 0.00 0.19 0.07
-6.6: 0.43 0.13 0.01 0.01 0.00 0.25 0.18
-6.4: 0.51 0.15 0.01 0.01 0.00 0.23 0.28
-6.2: 0.59 0.18 0.01 0.01 0.00 0.27 0.32
-6.0: 0.73 0.23 0.01 0.01 0.00 0.39 0.33
-5.8: 1.02 0.33 0.02 0.02 0.00 0.53 0.50
-5.6: 0.97 0.32 0.02 0.02 0.00 0.49 0.49
-5.4: 1.01 0.33 0.03 0.03 0.00 0.53 0.48
-5.2: 1.02 0.34 0.03 0.04 0.00 0.52 0.50
-5.0: 1.11 0.38 0.03 0.05 0.00 0.58 0.53
-4.8: 1.17 0.41 0.03 0.04 0.00 0.55 0.62
-4.6: 1.10 0.40 0.02 0.03 0.00 0.54 0.56
-4.4: 1.07 0.40 0.02 0.03 0.00 0.52 0.55
-4.2: 1.18 0.45 0.02 0.04 0.00 0.58 0.60
-4.0: 1.26 0.49 0.01 0.04 0.00 0.61 0.65
-3.8: 1.36 0.54 0.01 0.03 0.00 0.67 0.68
-3.6: 1.25 0.51 0.01 0.02 0.00 0.62 0.63
-3.4: 0.76 0.32 0.01 0.01 0.00 0.33 0.43
-3.2: 0.15 0.07 0.00 0.00 0.00 0.04 0.12
-2.8: 0.02 0.01 0.00 0.00 0.00 0.01 0.01
-2.6: 0.34 0.08 0.00 0.02 0.04 0.18 0.16
-2.4: 0.14 0.03 0.00 0.01 0.02 0.06 0.08
-2.2: 0.07 0.00 0.05 0.01 0.00 0.07 0.00
-2.0: 0.31 0.01 0.21 0.02 0.00 0.31 0.00
-1.8: 0.15 0.01 0.10 0.02 0.00 0.15 0.00
-1.6: 0.53 0.01 0.21 0.24 0.00 0.44 0.10
-1.4: 1.31 0.03 0.27 0.87 0.00 0.79 0.52
-1.2: 1.20 0.04 0.20 0.82 0.00 0.70 0.50
-1.0: 1.29 0.06 0.10 0.96 0.00 0.68 0.61
-0.8: 1.02 0.06 0.07 0.75 0.00 0.57 0.45
-0.6: 0.59 0.04 0.03 0.44 0.00 0.27 0.31
-0.4: 0.07 0.01 0.02 0.04 0.00 0.05 0.02
-0.2: 0.29 0.03 0.18 0.03 0.00 0.29 0.00
0.0: 0.18 0.02 0.11 0.02 0.00 0.18 0.00
0.2: 0.01 0.00 0.00 0.00 0.00 0.01 0.00
0.8: 0.10 0.01 0.07 0.00 0.00 0.10 0.00
1.0: 0.35 0.03 0.24 0.01 0.00 0.35 0.00
1.2: 0.05 0.00 0.03 0.00 0.00 0.05 0.00
1.8: 0.01 0.00 0.00 0.00 0.01 0.00 0.01
2.0: 0.04 0.01 0.00 0.00 0.03 0.02 0.03
2.2: 0.32 0.05 0.02 0.00 0.22 0.14 0.18
2.4: 0.29 0.03 0.08 0.00 0.12 0.09 0.20
2.6: 0.34 0.01 0.21 0.00 0.01 0.00 0.34
2.8: 0.31 0.01 0.20 0.00 0.00 0.00 0.31
3.0: 0.41 0.02 0.23 0.00 0.00 0.03 0.38
3.2: 0.72 0.04 0.24 0.00 0.01 0.23 0.50
3.4: 0.78 0.04 0.28 0.00 0.01 0.21 0.58
3.6: 0.31 0.01 0.13 0.00 0.00 0.06 0.25
3.8: 0.34 0.02 0.16 0.00 0.01 0.06 0.28
4.0: 0.50 0.03 0.14 0.00 0.09 0.17 0.33
4.2: 0.29 0.03 0.03 0.00 0.07 0.15 0.14
4.4: 0.19 0.02 0.02 0.00 0.02 0.10 0.09
4.6: 0.20 0.02 0.02 0.00 0.01 0.09 0.11
4.8: 0.34 0.03 0.01 0.00 0.02 0.20 0.14
5.0: 0.40 0.03 0.01 0.00 0.02 0.24 0.16
5.2: 0.35 0.02 0.00 0.00 0.01 0.23 0.12
5.4: 0.52 0.03 0.01 0.01 0.01 0.28 0.23
5.6: 0.55 0.03 0.01 0.01 0.02 0.27 0.28
5.8: 0.60 0.03 0.01 0.01 0.02 0.31 0.29
6.0: 0.58 0.03 0.01 0.01 0.02 0.30 0.28
6.2: 0.60 0.03 0.01 0.01 0.02 0.27 0.34
6.4: 0.62 0.04 0.01 0.01 0.02 0.29 0.34
6.6: 0.60 0.04 0.01 0.01 0.01 0.31 0.30

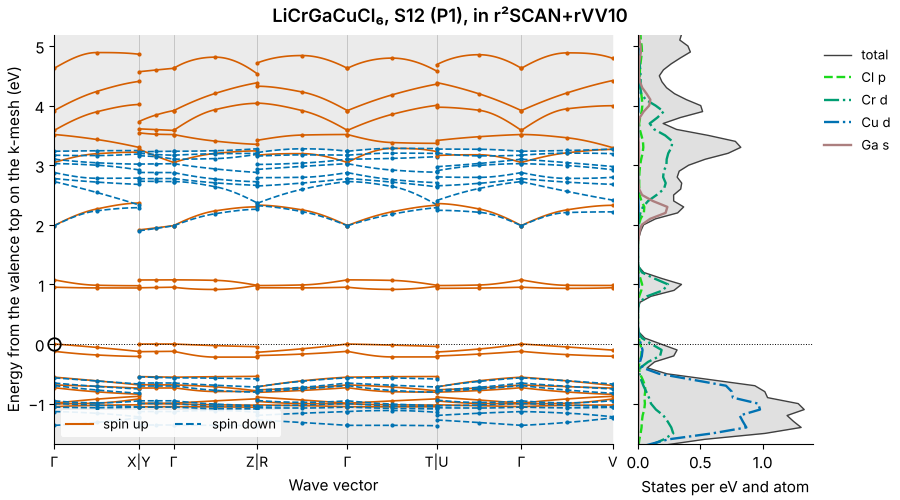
Bands and density of states of S12, in its cell of 20 atoms. The gap is 0.89 eV and indirect. The valence top lies at Γ with most weight on Cr d, and the conduction bottom at k = (0.50, 0.25, 0.50) in the calculated cell's axes with most on Cr d. Dots are calculated levels and lines join them in order of energy; only 16 bands round the valence top were kept for each spin, and any others lie in the grey areas. A ring marks the valence top.

S13, an ordered state, has 20 atoms in the cell that was calculated.
Relaxed:
P1; a 6.250, b 6.262, c 13.399, α 79.0, β 89.9, γ 61.7
Li 0.662 0.905 0.989
Li 0.007 0.254 0.986
Cr 0.255 0.057 0.757
Cr 0.925 0.726 0.757
Ga 0.446 0.333 0.345
Ga 0.395 0.471 0.162
Cu 0.546 0.470 0.638
Cu 0.127 0.949 0.420
Cl 0.894 0.483 0.647
Cl 0.673 0.637 0.873
Cl 0.313 0.272 0.874
Cl 0.193 0.819 0.648
Cl 0.530 0.119 0.648
Cl 0.700 0.190 0.090
Cl 0.989 0.962 0.866
Cl 0.120 0.312 0.407
Cl 0.768 0.959 0.409
Cl 0.372 0.843 0.105
Cl 0.040 0.516 0.097
Cl 0.480 0.599 0.430
Li has 6 Cl at 2.46–2.74 Å; Cr has 5 or 6 Cl at 2.38–2.84 Å (uncounted ones from 2.86); Ga has 3 Cl at 2.25–2.28 Å; Cu has 3 Cl at 2.22–2.28 Å.
By those neighbours, the Li polyhedra share edges with one another and form sheets; the Cr polyhedra share corners and edges with one another and form sheets; no two Ga share an anion; no two Cu share an anion. All the bonds between cations and anions together form sheets.
Volume 22.54 Å³/atom. Energy +3.1 meV/atom above DFT's lowest, where the learned potential had +2.0 above its own lowest of these.
On the final k-mesh, 4×4×2, the largest force is 0.012 eV/Å.
The gap is 1.04 eV, and the smallest direct one 1.09 eV.
The valence top lies at Γ in the up spin, and is 61% Cr d, 21% Cu d and 17% Cl p. Its inverse masses along x, y and z are 0.37, 0.62 and 0.02 per electron mass.
The conduction bottom lies at V in the up spin, and is 84% Cr d and 12% Cl p. Its inverse masses along x, y and z are 0.32, 0.00 and 0.07 per electron mass.
The net moment's size is 8.00 μB for the 20 atoms, with Cr 3.41 in the atoms' spheres.
The relaxation and the bands in r²SCAN+rVV10 took 17566 s on 16 CPU cores (Intel(R) Xeon(R) Processor).

S2, an ordered state of polymorph S7, has 20 atoms in the cell that was calculated.
Its relaxation, from the learned potential's structure, with the volume in Å³/atom, the pressure in GPa, the largest force in eV/Å and the energy in meV/atom above the last step's:
22.660 -0.14 0.352 +2.39
22.209 +0.31 0.350 +2.41
22.441 +0.07 0.052 +0.17
22.383 +0.13 0.025 +0.06
22.403 +0.15 0.023 +0.01
22.496 +0.02 0.032 +0.06
22.455 +0.10 0.013 0.00
Relaxed:
P1; a 6.259, b 6.265, c 13.388, α 77.8, β 89.7, γ 61.7
Li 0.348 0.630 0.977
Li 0.001 0.284 0.976
Cr 0.593 0.438 0.744
Cr 0.260 0.114 0.741
Ga 0.793 0.714 0.333
Ga 0.733 0.844 0.150
Cu 0.871 0.859 0.633
Cu 0.147 0.996 0.433
Cl 0.860 0.513 0.632
Cl 0.707 0.220 0.085
Cl 0.643 0.660 0.857
Cl 0.216 0.881 0.627
Cl 0.525 0.212 0.634
Cl 0.320 0.349 0.850
Cl 0.033 0.567 0.075
Cl 0.147 0.651 0.406
Cl 0.502 0.002 0.404
Cl 0.009 0.021 0.856
Cl 0.375 0.892 0.084
Cl 0.790 0.353 0.393
Li has 6 Cl at 2.46–2.75 Å; Cr has 6 Cl at 2.37–2.82 Å; Ga has 3 Cl at 2.24–2.27 Å; Cu has 3 or 4 Cl at 2.21–2.53 Å.
By those neighbours, the Li polyhedra share edges with one another and form sheets; the Cr polyhedra share edges with one another and form sheets; no two Ga share an anion; the Cu polyhedra share corners with one another and form isolated groups. All the bonds between cations and anions together form sheets.

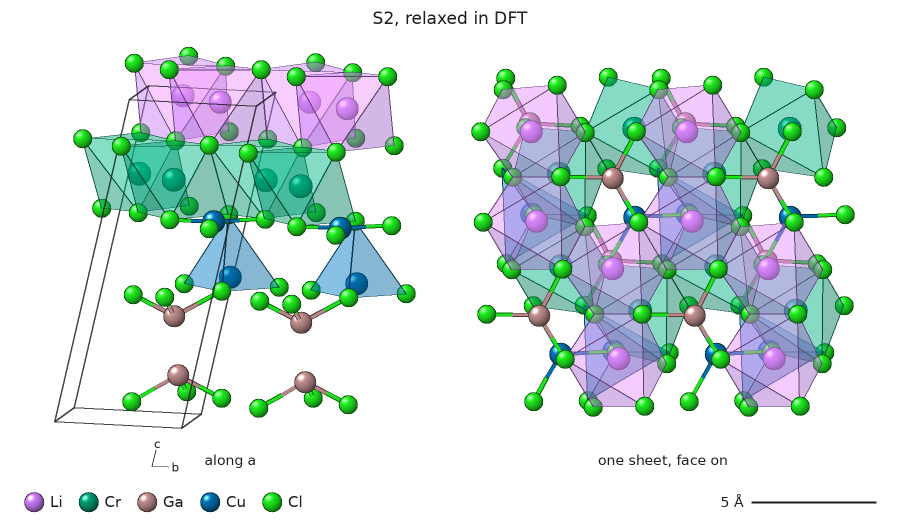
S2, relaxed in DFT, seen along a (left) and as one sheet, face on (right), with its conventional cell outlined. Polyhedra are drawn round Li, Cr and Cu where four to nine neighbours enclose it.

Volume 22.46 Å³/atom. Energy +1.1 meV/atom above DFT's lowest, where the learned potential had +0.6 above its own lowest of these.
On the final k-mesh, 5×4×2, the largest force is 0.020 eV/Å.
The gap is 1.05 eV, and the smallest direct one 1.10 eV.
The valence top lies at Γ in the up spin, and is 66% Cr d, 18% Cu d and 15% Cl p. Its inverse masses along x, y and z are 0.36, 0.46 and 0.00 per electron mass.
The conduction bottom lies at Y in the up spin, and is 84% Cr d and 12% Cl p. Its inverse masses along x, y and z are 0.20, 0.23 and 0.01 per electron mass.
The net moment's size is 8.00 μB for the 20 atoms, with Cr 3.41 in the atoms' spheres.
The relaxation and the bands in r²SCAN+rVV10 took 6010 s on 16 CPU cores (Intel(R) Xeon(R) Processor).
The bands nearest the valence top, in eV from it, for the up spin:
Γ: -0.99 -0.93 -0.89 -0.73 -0.58 -0.54 -0.09 0.00 1.14 1.28 2.23 3.16 3.74 3.85 3.91 4.72
X: -0.99 -0.93 -0.89 -0.72 -0.58 -0.54 -0.10 0.00 1.14 1.28 2.14 3.38 3.73 3.75 3.85 4.64
Y: -0.98 -0.88 -0.81 -0.80 -0.70 -0.63 -0.18 -0.09 1.05 1.21 2.58 3.46 3.63 4.19 4.35 4.71
Z: -0.94 -0.92 -0.78 -0.76 -0.72 -0.67 -0.15 -0.11 1.08 1.18 2.58 3.43 3.71 4.15 4.41 4.67
R: -1.00 -0.93 -0.82 -0.71 -0.67 -0.60 -0.21 -0.06 1.08 1.19 2.59 3.50 3.61 4.21 4.36 4.74
T: -1.00 -0.93 -0.82 -0.71 -0.68 -0.60 -0.21 -0.06 1.08 1.20 2.62 3.46 3.58 4.15 4.41 4.71
U: -0.94 -0.92 -0.78 -0.75 -0.72 -0.67 -0.16 -0.11 1.08 1.18 2.60 3.41 3.68 4.08 4.47 4.70
V: -0.98 -0.89 -0.81 -0.80 -0.69 -0.62 -0.17 -0.09 1.05 1.20 2.61 3.39 3.65 4.23 4.38 4.62
0.5 of the way from Γ to X: -0.99 -0.93 -0.89 -0.72 -0.58 -0.54 -0.09 0.00 1.14 1.28 2.18 3.26 3.73 3.83 3.87 4.68
0.5 of the way from Y to Γ: -0.99 -0.88 -0.82 -0.72 -0.71 -0.60 -0.17 -0.06 1.10 1.23 2.50 3.43 3.65 4.04 4.32 4.93
0.5 of the way from Γ to Z: -0.97 -0.90 -0.81 -0.72 -0.66 -0.65 -0.15 -0.08 1.12 1.22 2.51 3.41 3.70 4.00 4.35 4.74
0.5 of the way from R to Γ: -1.00 -0.90 -0.82 -0.72 -0.67 -0.61 -0.14 -0.04 1.07 1.19 2.52 3.40 3.78 4.02 4.36 4.74
0.5 of the way from Γ to T: -0.99 -0.90 -0.82 -0.72 -0.67 -0.61 -0.14 -0.04 1.07 1.19 2.52 3.41 3.76 3.97 4.36 4.83
0.5 of the way from U to Γ: -0.97 -0.90 -0.81 -0.71 -0.66 -0.65 -0.16 -0.08 1.12 1.22 2.52 3.40 3.68 4.02 4.35 4.78
0.5 of the way from Γ to V: -1.00 -0.88 -0.81 -0.72 -0.71 -0.60 -0.17 -0.06 1.10 1.23 2.49 3.46 3.67 3.99 4.34 4.83
The bands nearest the valence top, in eV from it, for the down spin:
Γ: -1.38 -1.04 -1.01 -0.91 -0.83 -0.72 -0.57 -0.54 2.22 2.71 3.06 3.11 3.18 3.22 3.31 3.32
X: -1.39 -1.04 -1.00 -0.91 -0.84 -0.70 -0.57 -0.54 2.13 2.71 3.06 3.14 3.19 3.24 3.32 3.34
Y: -1.37 -1.11 -1.02 -1.01 -0.88 -0.79 -0.72 -0.64 2.45 2.65 2.72 2.94 3.04 3.18 3.27 3.48
Z: -1.38 -1.10 -1.01 -0.96 -0.93 -0.76 -0.73 -0.67 2.47 2.62 2.73 3.00 3.06 3.15 3.27 3.45
R: -1.38 -1.08 -1.05 -0.99 -0.92 -0.77 -0.72 -0.59 2.28 2.62 2.87 3.04 3.13 3.20 3.36 3.41
T: -1.38 -1.09 -1.05 -0.99 -0.92 -0.76 -0.72 -0.59 2.29 2.60 2.88 3.02 3.12 3.22 3.37 3.42
U: -1.38 -1.10 -1.01 -0.96 -0.93 -0.76 -0.73 -0.67 2.50 2.58 2.73 2.98 3.06 3.16 3.29 3.45
V: -1.37 -1.10 -1.02 -1.01 -0.88 -0.79 -0.72 -0.64 2.50 2.60 2.72 2.96 3.05 3.17 3.27 3.43
0.5 of the way from Γ to X: -1.39 -1.04 -1.01 -0.91 -0.84 -0.71 -0.57 -0.54 2.17 2.71 3.06 3.13 3.19 3.23 3.32 3.34
0.5 of the way from Y to Γ: -1.38 -1.06 -1.02 -0.95 -0.89 -0.73 -0.69 -0.61 2.46 2.72 2.85 3.05 3.10 3.18 3.27 3.43
0.5 of the way from Γ to Z: -1.38 -1.05 -1.00 -0.96 -0.90 -0.72 -0.66 -0.65 2.46 2.75 2.83 3.05 3.13 3.18 3.27 3.38
0.5 of the way from R to Γ: -1.38 -1.06 -1.03 -0.93 -0.91 -0.73 -0.68 -0.60 2.48 2.66 2.96 3.00 3.12 3.21 3.26 3.38
0.5 of the way from Γ to T: -1.38 -1.06 -1.03 -0.93 -0.91 -0.73 -0.68 -0.60 2.46 2.67 2.96 2.99 3.11 3.21 3.27 3.37
0.5 of the way from U to Γ: -1.38 -1.05 -1.00 -0.96 -0.90 -0.72 -0.66 -0.65 2.47 2.73 2.84 3.06 3.12 3.18 3.28 3.40
0.5 of the way from Γ to V: -1.38 -1.06 -1.02 -0.95 -0.89 -0.73 -0.69 -0.61 2.45 2.74 2.83 3.05 3.11 3.18 3.27 3.42
The density of states per eV and atom, smeared by 0.1 eV, against the energy in eV from the valence top. An orbital's share counts only what lies in the atoms' spheres. Energies with no states are left out. Columns: total, Cl p, Cr d, Cu d, Ga s, up, down.
-8.0: 0.04 0.01 0.00 0.00 0.01 0.02 0.02
-7.4: 0.12 0.03 0.00 0.00 0.02 0.06 0.06
-7.2: 0.36 0.09 0.00 0.00 0.08 0.18 0.18
-7.0: 0.04 0.01 0.00 0.00 0.01 0.02 0.01
-6.8: 0.13 0.04 0.00 0.00 0.00 0.12 0.01
-6.6: 0.34 0.10 0.01 0.01 0.00 0.22 0.12
-6.4: 0.36 0.11 0.01 0.01 0.00 0.18 0.18
-6.2: 0.46 0.14 0.01 0.01 0.00 0.20 0.26
-6.0: 0.57 0.17 0.01 0.01 0.00 0.29 0.28
-5.8: 0.79 0.25 0.01 0.01 0.00 0.41 0.37
-5.6: 1.02 0.33 0.02 0.02 0.00 0.53 0.49
-5.4: 0.98 0.32 0.02 0.03 0.00 0.50 0.49
-5.2: 0.99 0.33 0.03 0.04 0.00 0.51 0.48
-5.0: 0.95 0.32 0.03 0.03 0.00 0.49 0.46
-4.8: 0.97 0.33 0.03 0.03 0.00 0.47 0.49
-4.6: 1.12 0.39 0.03 0.04 0.00 0.57 0.56
-4.4: 1.13 0.41 0.02 0.03 0.00 0.55 0.58
-4.2: 1.32 0.49 0.02 0.04 0.00 0.66 0.66
-4.0: 1.34 0.51 0.02 0.05 0.00 0.63 0.71
-3.8: 1.14 0.44 0.02 0.04 0.00 0.57 0.58
-3.6: 1.37 0.55 0.01 0.04 0.00 0.67 0.70
-3.4: 1.43 0.58 0.01 0.04 0.00 0.68 0.75
-3.2: 0.52 0.22 0.00 0.01 0.00 0.21 0.31
-3.0: 0.04 0.02 0.00 0.00 0.00 0.02 0.03
-2.4: 0.15 0.03 0.00 0.01 0.02 0.09 0.06
-2.2: 0.33 0.08 0.01 0.03 0.04 0.16 0.18
-2.0: 0.17 0.01 0.10 0.02 0.00 0.16 0.01
-1.8: 0.31 0.01 0.21 0.03 0.00 0.31 0.00
-1.6: 0.56 0.01 0.17 0.30 0.00 0.43 0.13
-1.4: 1.29 0.03 0.21 0.90 0.00 0.73 0.56
-1.2: 0.74 0.02 0.23 0.39 0.00 0.53 0.21
-1.0: 1.37 0.06 0.16 0.98 0.00 0.71 0.66
-0.8: 1.19 0.06 0.11 0.84 0.00 0.67 0.52
-0.6: 0.83 0.05 0.03 0.62 0.00 0.44 0.39
-0.4: 0.07 0.01 0.01 0.04 0.00 0.04 0.03
-0.2: 0.27 0.03 0.17 0.03 0.00 0.27 0.00
0.0: 0.21 0.02 0.13 0.02 0.00 0.21 0.00
0.2: 0.01 0.00 0.00 0.00 0.00 0.01 0.00
1.0: 0.16 0.01 0.11 0.00 0.00 0.16 0.00
1.2: 0.30 0.03 0.21 0.01 0.00 0.30 0.00
1.4: 0.04 0.00 0.02 0.00 0.00 0.04 0.00
2.2: 0.04 0.00 0.01 0.00 0.02 0.01 0.03
2.4: 0.27 0.03 0.05 0.00 0.14 0.08 0.18
2.6: 0.41 0.05 0.10 0.01 0.19 0.14 0.27
2.8: 0.29 0.01 0.16 0.00 0.02 0.01 0.28
3.0: 0.35 0.01 0.22 0.00 0.00 0.00 0.35
3.2: 0.52 0.02 0.34 0.00 0.00 0.02 0.50
3.4: 0.64 0.03 0.25 0.00 0.00 0.18 0.46
3.6: 0.74 0.04 0.24 0.00 0.00 0.21 0.53
3.8: 0.47 0.03 0.14 0.00 0.00 0.13 0.33
4.0: 0.28 0.02 0.11 0.00 0.01 0.09 0.19
4.2: 0.45 0.03 0.09 0.01 0.06 0.19 0.26
4.4: 0.37 0.04 0.02 0.01 0.08 0.17 0.20
4.6: 0.21 0.02 0.02 0.00 0.01 0.08 0.13
4.8: 0.29 0.02 0.01 0.00 0.01 0.19 0.10
5.0: 0.43 0.03 0.01 0.00 0.02 0.22 0.21
5.2: 0.42 0.03 0.01 0.00 0.02 0.25 0.16
5.4: 0.34 0.02 0.00 0.00 0.02 0.26 0.09
5.6: 0.46 0.02 0.01 0.01 0.01 0.26 0.21
5.8: 0.49 0.02 0.01 0.01 0.01 0.26 0.23
6.0: 0.58 0.03 0.01 0.01 0.01 0.28 0.30
6.2: 0.52 0.03 0.01 0.01 0.01 0.23 0.29
6.4: 0.63 0.03 0.01 0.01 0.01 0.30 0.33
6.6: 0.60 0.03 0.01 0.01 0.01 0.27 0.33

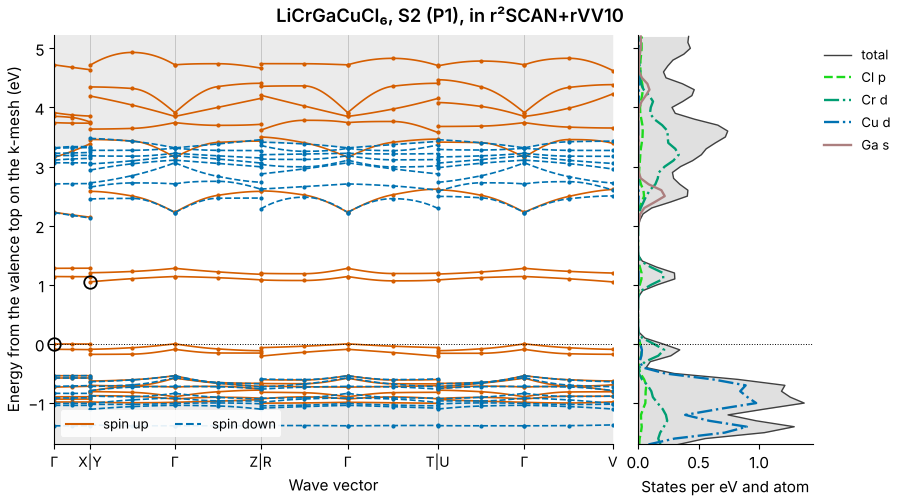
Bands and density of states of S2, in its cell of 20 atoms. The gap is 1.05 eV and indirect. The valence top lies at Γ with most weight on Cr d, and the conduction bottom at Y with most on Cr d. Dots are calculated levels and lines join them in order of energy; only 16 bands round the valence top were kept for each spin, and any others lie in the grey areas. Rings mark the band edges.

S21, an ordered state, has 40 atoms in the cell that was calculated.
Relaxed:
P1; a 6.256, b 6.263, c 26.329, α 84.8, β 89.9, γ 61.8
Li 0.451 0.494 0.511
Li 0.794 0.843 0.513
Li 0.100 0.996 0.007
Li 0.445 0.344 0.007
Cr 0.803 0.132 0.626
Cr 0.129 0.465 0.626
Cr 0.448 0.633 0.122
Cr 0.774 0.966 0.123
Ga 0.791 0.728 0.830
Ga 0.769 0.698 0.921
Ga 0.437 0.228 0.326
Ga 0.437 0.198 0.417
Cu 0.459 0.802 0.692
Cu 0.452 0.395 0.777
Cu 0.103 0.302 0.188
Cu 0.096 0.897 0.274
Cl 0.442 0.451 0.683
Cl 0.763 0.022 0.953
Cl 0.821 0.454 0.571
Cl 0.102 0.150 0.680
Cl 0.811 0.805 0.681
Cl 0.143 0.773 0.568
Cl 0.434 0.691 0.951
Cl 0.455 0.757 0.789
Cl 0.101 0.405 0.800
Cl 0.500 0.137 0.571
Cl 0.095 0.360 0.958
Cl 0.811 0.060 0.797
Cl 0.088 0.950 0.179
Cl 0.138 0.505 0.453
Cl 0.465 0.959 0.068
Cl 0.747 0.650 0.176
Cl 0.453 0.308 0.177
Cl 0.789 0.274 0.066
Cl 0.766 0.192 0.455
Cl 0.099 0.258 0.286
Cl 0.743 0.906 0.295
Cl 0.150 0.640 0.065
Cl 0.471 0.849 0.458
Cl 0.455 0.562 0.293
Li has 6 Cl at 2.46–2.82 Å; Cr has 6 Cl at 2.37–2.83 Å; Ga has 3 Cl at 2.24–2.28 Å; Cu has 4 Cl at 2.23–2.57 Å.
By those neighbours, the Li polyhedra share edges with one another and form sheets; the Cr polyhedra share edges with one another and form sheets; no two Ga share an anion; the Cu polyhedra share edges with one another and form isolated groups. All the bonds between cations and anions together form sheets.
Volume 22.61 Å³/atom. Energy +3.2 meV/atom above DFT's lowest, where the learned potential had +3.0 above its own lowest of these.
On the final k-mesh, 4×4×1, the largest force is 0.022 eV/Å.
The gap is 1.00 eV, and the smallest direct one 1.05 eV.
The valence top lies at k = (0.000, 0.000, 0.000) in the calculated cell's axes in the up spin, and is 64% Cr d, 19% Cu d and 16% Cl p, 2-fold degenerate or nearly so. Its inverse masses along x, y and z, as a mean over those bands, are 0.33, 0.47 and -0.01 per electron mass.
The conduction bottom lies at k = (0.000, 0.500, 0.000) in the calculated cell's axes in the up spin, and is 83% Cr d and 12% Cl p. Its inverse masses along x, y and z are 0.18, 0.20 and 0.03 per electron mass.
The net moment's size is 16.00 μB for the 40 atoms, with Cr 3.41 in the atoms' spheres.
The relaxation and the bands in r²SCAN+rVV10 took 21601 s on 16 CPU cores (AMD EPYC).

S4, an ordered state, has 20 atoms in the cell that was calculated.
Its relaxation, from the learned potential's structure, with the volume in Å³/atom, the pressure in GPa, the largest force in eV/Å and the energy in meV/atom above the last step's:
22.674 -0.18 0.364 +2.12
22.224 +0.29 0.365 +2.16
22.414 +0.15 0.030 +0.11
22.442 +0.14 0.027 +0.02
22.509 -0.07 0.020 +0.03
22.456 +0.04 0.009 0.00
Relaxed:
P1; a 6.242, b 6.255, c 13.395, α 96.4, β 97.0, γ 118.1
Li 0.895 0.461 0.988
Li 0.241 0.113 0.986
Cr 0.812 0.704 0.757
Cr 0.482 0.036 0.757
Ga 0.682 0.894 0.344
Ga 0.636 0.852 0.162
Cu 0.107 0.333 0.634
Cu 0.383 0.259 0.417
Cl 0.128 0.990 0.647
Cl 0.510 0.368 0.874
Cl 0.147 0.728 0.873
Cl 0.466 0.691 0.649
Cl 0.762 0.352 0.645
Cl 0.281 0.497 0.090
Cl 0.829 0.049 0.867
Cl 0.725 0.594 0.407
Cl 0.368 0.895 0.409
Cl 0.950 0.835 0.102
Cl 0.616 0.164 0.102
Cl 0.026 0.253 0.430
Li has 6 Cl at 2.46–2.70 Å; Cr has 6 Cl at 2.38–2.85 Å; Ga has 3 Cl at 2.24–2.29 Å; Cu has 3 or 4 Cl at 2.21–2.67 Å.
By those neighbours, the Li polyhedra share edges with one another and form sheets; the Cr polyhedra share edges with one another and form sheets; no two Ga share an anion; the Cu polyhedra share corners with one another and form isolated groups. All the bonds between cations and anions together form sheets.

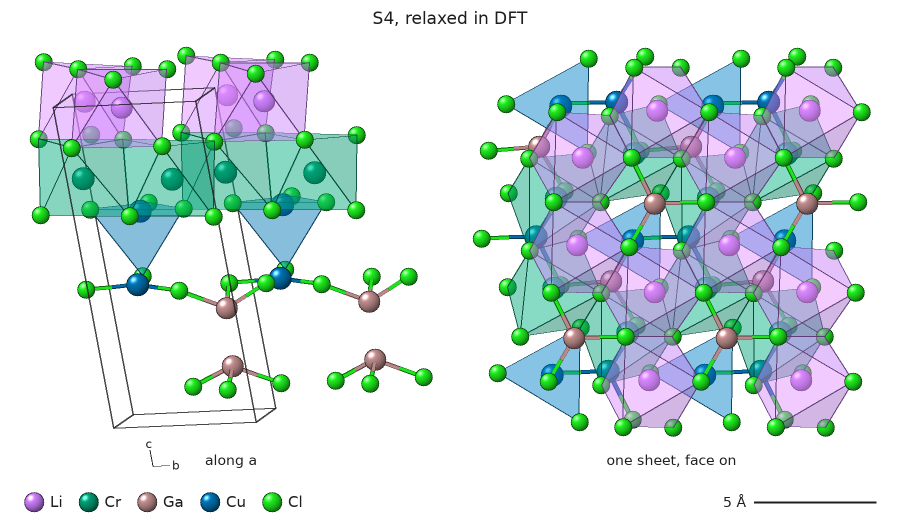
S4, relaxed in DFT, seen along a (left) and as one sheet, face on (right), with its conventional cell outlined. Polyhedra are drawn round Li, Cr and Cu where four to nine neighbours enclose it.

Volume 22.46 Å³/atom. Energy +1.7 meV/atom above DFT's lowest, where the learned potential had +0.7 above its own lowest of these.
On the final k-mesh, 4×4×2, the largest force is 0.007 eV/Å.
The gap is 1.07 eV, and the smallest direct one 1.11 eV.
The valence top lies at Γ in the up spin, and is 60% Cr d, 22% Cu d and 17% Cl p. Its inverse masses along x, y and z are 0.37, 0.64 and 0.03 per electron mass.
The conduction bottom lies at Z in the up spin, and is 84% Cr d and 11% Cl p. Its inverse masses along x, y and z are 0.06, 0.06 and 0.13 per electron mass.
The net moment's size is 8.00 μB for the 20 atoms, with Cr 3.41 in the atoms' spheres.
The relaxation and the bands in r²SCAN+rVV10 took 6157 s on 16 CPU cores (AMD EPYC).
The bands nearest the valence top, in eV from it, for the up spin:
Γ: -1.16 -1.07 -0.98 -0.98 -0.94 -0.88 -0.11 0.00 1.12 1.26 1.82 2.96 3.46 3.46 3.69 4.43
X: -1.16 -1.06 -0.98 -0.97 -0.94 -0.88 -0.11 0.00 1.12 1.26 1.76 3.17 3.38 3.46 3.58 4.40
Y: -1.21 -1.16 -1.07 -0.99 -0.88 -0.77 -0.17 -0.14 1.07 1.16 2.28 2.99 3.22 3.84 4.35 4.45
Z: -1.20 -1.08 -1.06 -0.99 -0.87 -0.78 -0.17 -0.13 1.07 1.16 2.29 2.98 3.17 3.82 4.39 4.47
R_2: -1.16 -1.11 -1.07 -0.98 -0.93 -0.73 -0.24 -0.07 1.09 1.16 2.25 3.05 3.18 3.91 4.24 4.46
T_2: -1.16 -1.11 -1.07 -0.98 -0.93 -0.73 -0.24 -0.07 1.08 1.16 2.27 3.04 3.18 3.95 4.12 4.47
U_2: -1.21 -1.08 -1.06 -0.98 -0.88 -0.79 -0.17 -0.14 1.07 1.16 2.25 3.01 3.17 3.83 4.38 4.42
V_2: -1.21 -1.16 -1.07 -0.98 -0.88 -0.78 -0.16 -0.14 1.07 1.16 2.24 3.03 3.20 3.85 4.26 4.44
0.5 of the way from Γ to X: -1.16 -1.07 -0.98 -0.97 -0.94 -0.88 -0.11 0.00 1.12 1.26 1.79 3.05 3.42 3.46 3.64 4.42
0.5 of the way from Y to Γ: -1.14 -1.11 -1.07 -0.99 -0.88 -0.83 -0.16 -0.10 1.11 1.20 2.12 3.06 3.25 3.86 4.10 4.40
0.5 of the way from Γ to Z: -1.17 -1.09 -1.03 -0.99 -0.88 -0.84 -0.15 -0.10 1.11 1.20 2.13 3.05 3.25 3.85 4.11 4.41
0.5 of the way from R_2 to Γ: -1.16 -1.09 -1.06 -1.01 -0.89 -0.83 -0.17 -0.04 1.07 1.15 2.13 3.06 3.35 3.92 4.12 4.38
0.5 of the way from Γ to T_2: -1.16 -1.09 -1.06 -1.01 -0.88 -0.83 -0.16 -0.04 1.08 1.15 2.15 3.04 3.35 3.91 4.13 4.39
0.5 of the way from U_2 to Γ: -1.17 -1.09 -1.03 -0.99 -0.88 -0.84 -0.16 -0.10 1.11 1.19 2.13 3.07 3.27 3.85 4.09 4.40
0.5 of the way from Γ to V_2: -1.14 -1.11 -1.07 -0.99 -0.88 -0.84 -0.16 -0.10 1.11 1.20 2.13 3.09 3.28 3.84 4.08 4.40
The bands nearest the valence top, in eV from it, for the down spin:
Γ: -1.53 -1.36 -1.29 -1.08 -1.00 -0.98 -0.91 -0.85 1.82 2.70 3.01 3.04 3.15 3.17 3.20 3.30
X: -1.53 -1.36 -1.29 -1.08 -1.00 -0.98 -0.91 -0.85 1.75 2.71 3.03 3.12 3.17 3.18 3.26 3.29
Y: -1.49 -1.34 -1.30 -1.26 -1.16 -1.07 -1.02 -0.91 2.25 2.50 2.69 2.96 3.02 3.04 3.13 3.23
Z: -1.53 -1.37 -1.32 -1.27 -1.10 -1.06 -1.01 -0.91 2.26 2.50 2.71 2.98 3.00 3.03 3.12 3.21
R_2: -1.48 -1.39 -1.32 -1.25 -1.09 -1.05 -0.98 -0.94 2.12 2.42 2.85 3.02 3.03 3.13 3.20 3.24
T_2: -1.48 -1.39 -1.32 -1.25 -1.10 -1.06 -0.98 -0.94 2.25 2.32 2.85 2.93 3.07 3.13 3.17 3.31
U_2: -1.53 -1.37 -1.32 -1.27 -1.10 -1.06 -1.00 -0.91 2.24 2.54 2.69 2.87 3.01 3.07 3.18 3.24
V_2: -1.49 -1.34 -1.30 -1.26 -1.16 -1.06 -1.02 -0.91 2.23 2.53 2.69 2.88 3.03 3.10 3.18 3.25
0.5 of the way from Γ to X: -1.53 -1.36 -1.29 -1.08 -1.00 -0.98 -0.91 -0.85 1.78 2.71 3.03 3.08 3.16 3.18 3.22 3.29
0.5 of the way from Y to Γ: -1.51 -1.35 -1.29 -1.14 -1.11 -1.04 -0.98 -0.91 2.10 2.71 2.82 3.02 3.09 3.13 3.16 3.25
0.5 of the way from Γ to Z: -1.53 -1.36 -1.31 -1.18 -1.06 -1.04 -0.96 -0.91 2.10 2.70 2.81 3.02 3.08 3.13 3.18 3.25
0.5 of the way from R_2 to Γ: -1.50 -1.36 -1.31 -1.16 -1.08 -1.04 -0.96 -0.92 2.08 2.66 2.92 2.98 3.01 3.17 3.21 3.25
0.5 of the way from Γ to T_2: -1.50 -1.36 -1.31 -1.16 -1.08 -1.04 -0.97 -0.92 2.12 2.63 2.94 2.98 3.04 3.10 3.20 3.23
0.5 of the way from U_2 to Γ: -1.53 -1.36 -1.31 -1.18 -1.06 -1.04 -0.96 -0.91 2.11 2.69 2.84 3.03 3.06 3.14 3.17 3.27
0.5 of the way from Γ to V_2: -1.51 -1.35 -1.29 -1.14 -1.11 -1.04 -0.98 -0.91 2.10 2.69 2.84 3.02 3.06 3.15 3.17 3.27
The density of states per eV and atom, smeared by 0.1 eV, against the energy in eV from the valence top. An orbital's share counts only what lies in the atoms' spheres. Energies with no states are left out. Columns: total, Cl p, Cr d, Cu d, Ga s, up, down.
-7.8: 0.08 0.02 0.00 0.00 0.02 0.04 0.04
-7.6: 0.38 0.09 0.00 0.00 0.08 0.19 0.19
-7.4: 0.04 0.01 0.00 0.00 0.01 0.02 0.02
-7.0: 0.02 0.01 0.00 0.00 0.00 0.02 0.00
-6.8: 0.20 0.06 0.01 0.00 0.00 0.17 0.03
-6.6: 0.44 0.13 0.01 0.01 0.00 0.24 0.20
-6.4: 0.54 0.16 0.01 0.01 0.00 0.27 0.27
-6.2: 0.51 0.16 0.01 0.01 0.00 0.24 0.28
-6.0: 0.79 0.25 0.01 0.01 0.00 0.41 0.38
-5.8: 1.03 0.33 0.01 0.02 0.00 0.52 0.51
-5.6: 0.96 0.31 0.02 0.02 0.00 0.50 0.45
-5.4: 0.95 0.31 0.02 0.03 0.00 0.47 0.47
-5.2: 1.01 0.34 0.03 0.04 0.00 0.54 0.47
-5.0: 1.09 0.37 0.03 0.04 0.00 0.54 0.55
-4.8: 1.13 0.40 0.03 0.04 0.00 0.56 0.57
-4.6: 1.28 0.46 0.03 0.05 0.00 0.67 0.62
-4.4: 1.32 0.49 0.02 0.05 0.00 0.67 0.65
-4.2: 1.43 0.54 0.02 0.04 0.00 0.68 0.75
-4.0: 1.31 0.51 0.02 0.04 0.00 0.62 0.69
-3.8: 1.23 0.50 0.02 0.02 0.00 0.61 0.63
-3.6: 1.00 0.42 0.01 0.01 0.00 0.47 0.53
-3.4: 0.68 0.29 0.01 0.01 0.00 0.28 0.39
-3.2: 0.09 0.04 0.00 0.00 0.00 0.02 0.07
-2.8: 0.14 0.03 0.00 0.01 0.02 0.08 0.06
-2.6: 0.34 0.08 0.00 0.03 0.04 0.16 0.18
-2.4: 0.02 0.01 0.00 0.00 0.00 0.01 0.01
-2.2: 0.01 0.00 0.01 0.00 0.00 0.01 0.00
-2.0: 0.19 0.01 0.12 0.02 0.00 0.18 0.00
-1.8: 0.46 0.01 0.21 0.18 0.00 0.38 0.08
-1.6: 1.32 0.03 0.16 0.97 0.00 0.79 0.53
-1.4: 1.22 0.04 0.20 0.84 0.00 0.72 0.51
-1.2: 1.41 0.06 0.25 0.90 0.00 0.85 0.56
-1.0: 1.32 0.08 0.16 0.89 0.00 0.66 0.66
-0.8: 0.53 0.03 0.11 0.31 0.00 0.37 0.16
-0.6: 0.04 0.00 0.01 0.02 0.00 0.03 0.00
-0.4: 0.02 0.00 0.01 0.00 0.00 0.02 0.00
-0.2: 0.30 0.03 0.19 0.02 0.00 0.30 0.00
0.0: 0.18 0.02 0.11 0.01 0.00 0.18 0.00
0.2: 0.01 0.00 0.00 0.00 0.00 0.01 0.00
1.0: 0.18 0.02 0.12 0.00 0.00 0.18 0.00
1.2: 0.30 0.03 0.20 0.01 0.00 0.30 0.00
1.4: 0.02 0.00 0.02 0.00 0.00 0.02 0.00
1.6: 0.01 0.00 0.00 0.00 0.00 0.00 0.00
1.8: 0.03 0.00 0.00 0.00 0.02 0.01 0.01
2.0: 0.12 0.02 0.00 0.00 0.09 0.05 0.07
2.2: 0.31 0.05 0.01 0.01 0.24 0.16 0.15
2.4: 0.12 0.01 0.04 0.00 0.04 0.03 0.09
2.6: 0.19 0.01 0.11 0.00 0.00 0.00 0.19
2.8: 0.32 0.01 0.17 0.00 0.00 0.02 0.30
3.0: 0.68 0.04 0.22 0.01 0.01 0.19 0.49
3.2: 0.88 0.05 0.34 0.01 0.01 0.22 0.66
3.4: 0.55 0.03 0.26 0.00 0.00 0.08 0.47
3.6: 0.40 0.01 0.24 0.00 0.00 0.03 0.37
3.8: 0.41 0.03 0.12 0.00 0.08 0.15 0.26
4.0: 0.45 0.03 0.11 0.00 0.08 0.16 0.29
4.2: 0.36 0.02 0.09 0.00 0.03 0.14 0.22
4.4: 0.46 0.04 0.02 0.01 0.05 0.22 0.23
4.6: 0.32 0.03 0.01 0.00 0.02 0.16 0.16
4.8: 0.26 0.02 0.01 0.00 0.01 0.16 0.10
5.0: 0.27 0.02 0.01 0.00 0.01 0.14 0.14
5.2: 0.35 0.02 0.01 0.00 0.01 0.28 0.07
5.4: 0.50 0.03 0.01 0.00 0.01 0.30 0.20
5.6: 0.54 0.03 0.01 0.01 0.02 0.31 0.23
5.8: 0.61 0.03 0.01 0.01 0.03 0.28 0.32
6.0: 0.62 0.03 0.01 0.01 0.03 0.29 0.33
6.2: 0.62 0.03 0.01 0.01 0.02 0.30 0.32
6.4: 0.55 0.03 0.01 0.00 0.02 0.23 0.31
6.6: 0.47 0.03 0.01 0.00 0.01 0.21 0.26

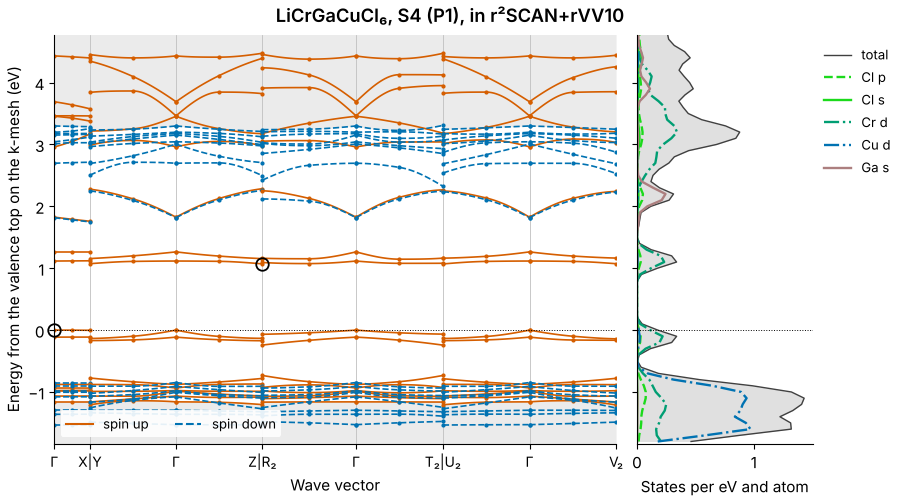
Bands and density of states of S4, in its cell of 20 atoms. The gap is 1.07 eV and indirect. The valence top lies at Γ with most weight on Cr d, and the conduction bottom at Z with most on Cr d. Dots are calculated levels and lines join them in order of energy; only 16 bands round the valence top were kept for each spin, and any others lie in the grey areas. Rings mark the band edges.

S443, an ordered state, has 20 atoms in the cell that was calculated.
Relaxed:
P1; a 5.959, b 6.027, c 14.138, α 89.3, β 86.5, γ 61.8
Li 0.418 0.502 0.105
Li 0.473 0.629 0.407
Cr 0.786 0.885 0.215
Cr 0.101 0.262 0.287
Ga 0.260 0.609 0.676
Ga 0.348 0.400 0.827
Cu 0.971 0.277 0.576
Cu 0.993 0.005 0.930
Cl 0.862 0.667 0.363
Cl 0.729 0.086 0.069
Cl 0.020 0.481 0.140
Cl 0.564 0.283 0.293
Cl 0.163 0.057 0.433
Cl 0.693 0.024 0.830
Cl 0.319 0.871 0.205
Cl 0.544 0.384 0.552
Cl 0.238 0.993 0.677
Cl 0.021 0.367 0.898
Cl 0.378 0.660 0.940
Cl 0.904 0.675 0.609
Li has 4 Cl at 2.35–2.48 Å; Cr has 4 Cl at 2.34–2.40 Å; Ga has 3 Cl at 2.23–2.33 Å; Cu has 4 Cl at 2.26–2.36 Å.
By those neighbours, no two Li share an anion; the Cr polyhedra share edges with one another and form isolated groups; no two Ga share an anion; no two Cu share an anion. All the bonds between cations and anions together form sheets.
Volume 22.32 Å³/atom. Energy +12.3 meV/atom above DFT's lowest, where the learned potential had +13.8 above its own lowest of these.
On the final k-mesh, 5×5×2, the largest force is 0.019 eV/Å.
The gap is 1.27 eV, and the smallest direct one 1.35 eV.
The valence top lies at R_2 in the up spin, and is 75% Cr d, 13% Cu d and 11% Cl p. Its inverse masses along x, y and z are 0.12, 0.55 and 0.06 per electron mass.
The conduction bottom lies at Y in the up spin, and is 84% Cr d and 13% Cl p. Its inverse masses along x, y and z are 0.23, 0.15 and 0.03 per electron mass.
The net moment's size is 8.00 μB for the 20 atoms, with Cr 3.41 in the atoms' spheres.
The relaxation and the bands in r²SCAN+rVV10 took 14335 s on 16 CPU cores (Intel(R) Xeon(R) Processor).

S5, an ordered state, has 20 atoms in the cell that was calculated.
Its relaxation, from the learned potential's structure, with the volume in Å³/atom, the pressure in GPa, the largest force in eV/Å and the energy in meV/atom above the last step's:
22.683 -0.18 0.343 +2.31
22.232 +0.28 0.344 +2.28
22.426 +0.12 0.044 +0.10
22.468 +0.08 0.017 0.00
Relaxed:
P1; a 6.252, b 6.279, c 13.029, α 91.5, β 91.4, γ 118.4
Li 0.965 0.662 0.019
Li 0.313 0.316 0.019
Cr 0.309 0.990 0.253
Cr 0.642 0.665 0.251
Ga 0.648 0.992 0.662
Ga 0.635 0.985 0.846
Cu 0.964 0.323 0.359
Cu 0.307 0.318 0.568
Cl 0.949 0.666 0.364
Cl 0.651 0.368 0.138
Cl 0.330 0.682 0.145
Cl 0.308 0.301 0.367
Cl 0.618 0.970 0.360
Cl 0.962 0.313 0.921
Cl 0.017 0.005 0.138
Cl 0.316 0.679 0.585
Cl 0.972 0.974 0.600
Cl 0.301 0.983 0.909
Cl 0.631 0.652 0.910
Cl 0.670 0.327 0.595
Li has 6 Cl at 2.47–2.75 Å; Cr has 6 Cl at 2.37–2.82 Å; Ga has 3 Cl at 2.24–2.28 Å; Cu has 3 or 4 Cl at 2.20–2.62 Å.
By those neighbours, the Li polyhedra share edges with one another and form sheets; the Cr polyhedra share edges with one another and form sheets; no two Ga share an anion; the Cu polyhedra share corners with one another and form isolated groups. All the bonds between cations and anions together form sheets.

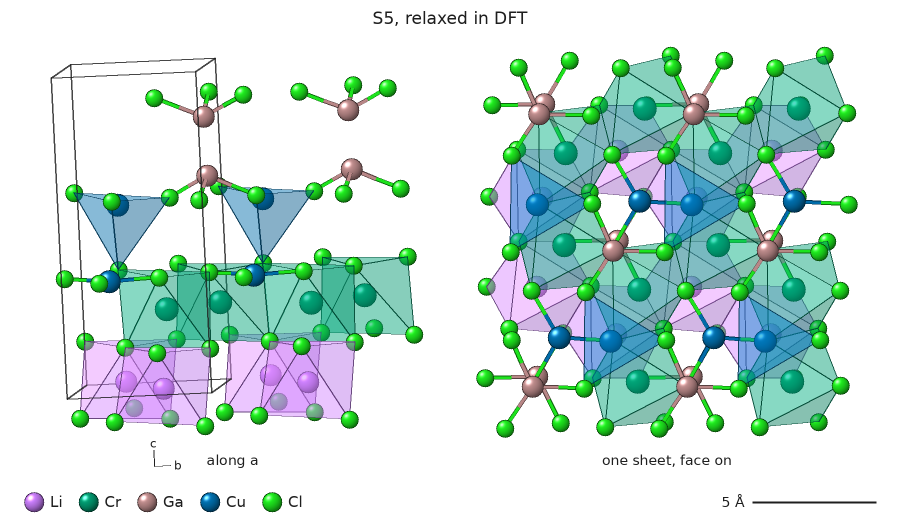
S5, relaxed in DFT, seen along a (left) and as one sheet, face on (right), with its conventional cell outlined. Polyhedra are drawn round Li, Cr and Cu where four to nine neighbours enclose it.

Volume 22.47 Å³/atom. Energy +1.5 meV/atom above DFT's lowest, where the learned potential had +0.9 above its own lowest of these.
On the final k-mesh, 4×4×2, the largest force is 0.017 eV/Å.
The gap is 1.05 eV, and the smallest direct one 1.10 eV.
The valence top lies at Γ in the up spin, and is 66% Cr d, 17% Cu d and 16% Cl p. Its inverse masses along x, y and z are 0.25, 0.68 and 0.04 per electron mass.
The conduction bottom lies at X in the up spin, and is 84% Cr d and 12% Cl p. Its inverse masses along x, y and z are 0.41, -0.05 and 0.00 per electron mass.
The net moment's size is 8.00 μB for the 20 atoms, with Cr 3.41 in the atoms' spheres.
The relaxation and the bands in r²SCAN+rVV10 took 5425 s on 16 CPU cores (AMD EPYC).
The bands nearest the valence top, in eV from it, for the up spin:
Γ: -1.02 -0.93 -0.91 -0.82 -0.61 -0.56 -0.08 0.00 1.13 1.28 2.17 3.15 3.69 3.77 3.89 4.72
X: -0.98 -0.92 -0.84 -0.81 -0.75 -0.69 -0.17 -0.10 1.05 1.20 2.56 3.34 3.62 4.06 4.46 4.59
Y: -1.02 -0.93 -0.91 -0.81 -0.61 -0.56 -0.08 0.00 1.12 1.28 2.10 3.38 3.68 3.73 3.79 4.65
Z: -1.01 -0.94 -0.82 -0.80 -0.76 -0.68 -0.16 -0.12 1.08 1.17 2.57 3.37 3.57 4.04 4.50 4.67
R_2: -1.03 -0.95 -0.86 -0.80 -0.69 -0.63 -0.20 -0.06 1.08 1.19 2.53 3.46 3.53 4.24 4.31 4.71
T_2: -1.00 -0.94 -0.82 -0.81 -0.76 -0.68 -0.15 -0.12 1.08 1.17 2.54 3.40 3.58 4.09 4.41 4.73
U_2: -1.02 -0.96 -0.86 -0.80 -0.70 -0.62 -0.20 -0.07 1.07 1.20 2.57 3.42 3.51 4.20 4.39 4.70
V_2: -0.99 -0.92 -0.85 -0.80 -0.74 -0.70 -0.18 -0.10 1.05 1.19 2.54 3.38 3.64 4.14 4.32 4.73
0.5 of the way from Γ to X: -1.02 -0.91 -0.84 -0.78 -0.70 -0.69 -0.17 -0.07 1.10 1.22 2.47 3.35 3.63 4.01 4.29 4.80
0.5 of the way from Y to Γ: -1.02 -0.93 -0.91 -0.81 -0.61 -0.56 -0.08 0.00 1.13 1.28 2.13 3.25 3.70 3.76 3.83 4.69
0.5 of the way from Γ to Z: -1.03 -0.93 -0.82 -0.78 -0.73 -0.64 -0.16 -0.09 1.11 1.21 2.47 3.38 3.58 4.00 4.30 4.89
0.5 of the way from R_2 to Γ: -1.02 -0.92 -0.85 -0.76 -0.74 -0.63 -0.14 -0.04 1.07 1.18 2.45 3.40 3.68 4.01 4.35 4.83
0.5 of the way from Γ to T_2: -1.03 -0.93 -0.81 -0.78 -0.74 -0.64 -0.16 -0.08 1.12 1.21 2.45 3.44 3.58 3.96 4.29 4.81
0.5 of the way from U_2 to Γ: -1.02 -0.92 -0.85 -0.76 -0.74 -0.63 -0.13 -0.04 1.06 1.19 2.47 3.36 3.67 4.00 4.34 4.91
0.5 of the way from Γ to V_2: -1.02 -0.91 -0.83 -0.78 -0.70 -0.69 -0.17 -0.07 1.10 1.22 2.45 3.39 3.65 3.94 4.29 4.80
The bands nearest the valence top, in eV from it, for the down spin:
Γ: -1.39 -1.09 -1.03 -0.93 -0.84 -0.81 -0.60 -0.56 2.16 2.71 3.05 3.12 3.18 3.24 3.28 3.33
X: -1.39 -1.13 -1.03 -1.02 -0.90 -0.83 -0.80 -0.71 2.50 2.54 2.73 2.98 3.06 3.16 3.28 3.37
Y: -1.39 -1.09 -1.04 -0.93 -0.84 -0.80 -0.60 -0.56 2.08 2.71 3.06 3.13 3.19 3.23 3.32 3.33
Z: -1.39 -1.11 -1.04 -1.00 -0.94 -0.83 -0.80 -0.68 2.49 2.54 2.74 2.98 3.05 3.17 3.28 3.39
R_2: -1.38 -1.11 -1.08 -1.02 -0.93 -0.82 -0.81 -0.64 2.24 2.59 2.87 3.06 3.12 3.20 3.37 3.41
T_2: -1.39 -1.10 -1.04 -1.00 -0.94 -0.83 -0.81 -0.68 2.46 2.60 2.73 2.97 3.05 3.15 3.26 3.41
U_2: -1.39 -1.11 -1.07 -1.01 -0.93 -0.82 -0.81 -0.64 2.30 2.54 2.87 3.02 3.11 3.21 3.36 3.38
V_2: -1.39 -1.13 -1.04 -1.02 -0.91 -0.83 -0.80 -0.71 2.46 2.60 2.71 2.93 3.05 3.17 3.27 3.43
0.5 of the way from Γ to X: -1.39 -1.09 -1.04 -0.97 -0.90 -0.82 -0.70 -0.69 2.43 2.72 2.83 3.05 3.12 3.16 3.26 3.39
0.5 of the way from Y to Γ: -1.39 -1.09 -1.04 -0.93 -0.84 -0.80 -0.60 -0.56 2.12 2.71 3.06 3.13 3.18 3.24 3.32 3.33
0.5 of the way from Γ to Z: -1.39 -1.07 -1.05 -0.98 -0.91 -0.82 -0.73 -0.65 2.42 2.74 2.83 3.04 3.11 3.18 3.28 3.40
0.5 of the way from R_2 to Γ: -1.39 -1.09 -1.06 -0.97 -0.91 -0.81 -0.73 -0.64 2.40 2.68 2.94 3.00 3.11 3.21 3.25 3.41
0.5 of the way from Γ to T_2: -1.39 -1.07 -1.04 -0.98 -0.91 -0.82 -0.73 -0.65 2.41 2.72 2.86 3.05 3.11 3.17 3.27 3.42
0.5 of the way from U_2 to Γ: -1.39 -1.09 -1.06 -0.96 -0.91 -0.81 -0.73 -0.64 2.43 2.65 2.96 2.99 3.11 3.21 3.25 3.34
0.5 of the way from Γ to V_2: -1.39 -1.09 -1.04 -0.97 -0.90 -0.81 -0.70 -0.69 2.42 2.71 2.84 3.07 3.10 3.17 3.27 3.42
The density of states per eV and atom, smeared by 0.1 eV, against the energy in eV from the valence top. An orbital's share counts only what lies in the atoms' spheres. Energies with no states are left out. Columns: total, Cl p, Cr d, Cu d, Ga s, up, down.
-8.0: 0.01 0.00 0.00 0.00 0.00 0.01 0.01
-7.4: 0.22 0.05 0.00 0.00 0.05 0.11 0.11
-7.2: 0.26 0.06 0.00 0.00 0.06 0.13 0.13
-7.0: 0.02 0.00 0.00 0.00 0.00 0.01 0.00
-6.8: 0.13 0.04 0.00 0.00 0.00 0.12 0.01
-6.6: 0.34 0.10 0.01 0.01 0.00 0.22 0.12
-6.4: 0.35 0.10 0.01 0.01 0.00 0.17 0.17
-6.2: 0.49 0.15 0.01 0.01 0.00 0.21 0.28
-6.0: 0.60 0.18 0.01 0.01 0.00 0.31 0.29
-5.8: 0.85 0.27 0.01 0.01 0.00 0.45 0.40
-5.6: 1.03 0.33 0.02 0.02 0.00 0.53 0.50
-5.4: 0.97 0.32 0.02 0.03 0.00 0.48 0.49
-5.2: 0.93 0.31 0.03 0.03 0.00 0.49 0.44
-5.0: 0.94 0.32 0.03 0.03 0.00 0.49 0.45
-4.8: 1.04 0.36 0.03 0.03 0.00 0.50 0.54
-4.6: 1.17 0.41 0.03 0.04 0.00 0.59 0.57
-4.4: 1.14 0.41 0.02 0.03 0.00 0.56 0.58
-4.2: 1.31 0.49 0.02 0.04 0.00 0.65 0.67
-4.0: 1.39 0.53 0.02 0.05 0.00 0.66 0.73
-3.8: 1.17 0.46 0.02 0.03 0.00 0.58 0.59
-3.6: 1.48 0.59 0.01 0.04 0.00 0.72 0.76
-3.4: 1.24 0.51 0.01 0.03 0.00 0.58 0.66
-3.2: 0.39 0.17 0.00 0.00 0.00 0.15 0.24
-3.0: 0.02 0.01 0.00 0.00 0.00 0.01 0.01
-2.6: 0.01 0.00 0.00 0.00 0.00 0.01 0.00
-2.4: 0.27 0.06 0.00 0.02 0.03 0.15 0.12
-2.2: 0.22 0.05 0.01 0.02 0.03 0.10 0.12
-2.0: 0.17 0.01 0.10 0.02 0.00 0.17 0.00
-1.8: 0.31 0.01 0.21 0.03 0.00 0.31 0.00
-1.6: 0.56 0.01 0.16 0.31 0.00 0.43 0.13
-1.4: 1.29 0.03 0.21 0.90 0.00 0.72 0.56
-1.2: 0.86 0.03 0.24 0.48 0.00 0.60 0.27
-1.0: 1.42 0.07 0.16 1.01 0.00 0.74 0.69
-0.8: 1.32 0.07 0.11 0.95 0.00 0.73 0.60
-0.6: 0.55 0.04 0.03 0.40 0.00 0.30 0.24
-0.4: 0.04 0.00 0.01 0.02 0.00 0.03 0.01
-0.2: 0.27 0.03 0.17 0.02 0.00 0.27 0.00
0.0: 0.21 0.02 0.13 0.02 0.00 0.21 0.00
0.2: 0.01 0.00 0.00 0.00 0.00 0.01 0.00
1.0: 0.17 0.02 0.11 0.00 0.00 0.17 0.00
1.2: 0.30 0.03 0.20 0.01 0.00 0.30 0.00
1.4: 0.03 0.00 0.02 0.00 0.00 0.03 0.00
2.0: 0.01 0.00 0.00 0.00 0.01 0.01 0.01
2.2: 0.05 0.01 0.01 0.00 0.03 0.01 0.04
2.4: 0.33 0.04 0.04 0.00 0.20 0.12 0.21
2.6: 0.34 0.03 0.10 0.00 0.14 0.10 0.24
2.8: 0.28 0.01 0.17 0.00 0.01 0.00 0.28
3.0: 0.35 0.01 0.22 0.00 0.00 0.00 0.34
3.2: 0.57 0.02 0.34 0.00 0.00 0.04 0.53
3.4: 0.70 0.04 0.25 0.00 0.00 0.21 0.49
3.6: 0.75 0.04 0.24 0.00 0.00 0.21 0.54
3.8: 0.38 0.02 0.14 0.00 0.00 0.09 0.30
4.0: 0.29 0.02 0.10 0.00 0.02 0.12 0.17
4.2: 0.47 0.03 0.10 0.01 0.08 0.16 0.31
4.4: 0.30 0.03 0.02 0.01 0.05 0.15 0.15
4.6: 0.22 0.02 0.02 0.00 0.01 0.10 0.12
4.8: 0.34 0.03 0.01 0.00 0.02 0.20 0.14
5.0: 0.44 0.03 0.01 0.01 0.04 0.23 0.22
5.2: 0.43 0.03 0.01 0.00 0.02 0.28 0.15
5.4: 0.35 0.02 0.01 0.00 0.01 0.24 0.11
5.6: 0.47 0.02 0.01 0.00 0.01 0.27 0.20
5.8: 0.48 0.02 0.01 0.00 0.01 0.27 0.21
6.0: 0.57 0.03 0.01 0.01 0.01 0.26 0.31
6.2: 0.56 0.03 0.01 0.01 0.01 0.24 0.32
6.4: 0.62 0.03 0.01 0.01 0.02 0.29 0.32
6.6: 0.63 0.04 0.01 0.01 0.01 0.29 0.34

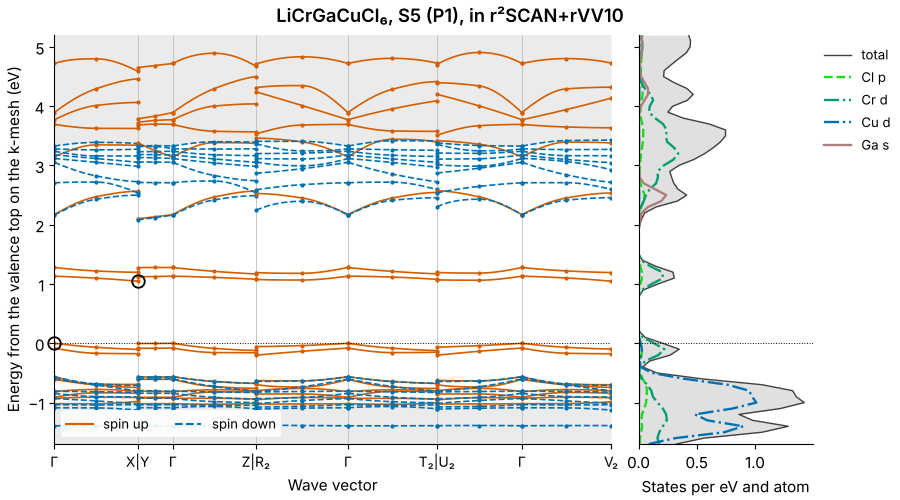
Bands and density of states of S5, in its cell of 20 atoms. The gap is 1.05 eV and indirect. The valence top lies at Γ with most weight on Cr d, and the conduction bottom at X with most on Cr d. Dots are calculated levels and lines join them in order of energy; only 16 bands round the valence top were kept for each spin, and any others lie in the grey areas. Rings mark the band edges.

S6, an ordered state, has 20 atoms in the cell that was calculated.
Its relaxation, from the learned potential's structure, with the volume in Å³/atom, the pressure in GPa, the largest force in eV/Å and the energy in meV/atom above the last step's:
22.665 -0.17 0.366 +2.11
22.214 +0.30 0.367 +2.16
22.410 +0.22 0.038 +0.10
22.488 -0.01 0.015 +0.02
22.431 +0.10 0.016 0.00
Relaxed:
P1; a 6.236, b 6.265, c 13.129, α 85.7, β 83.4, γ 61.7
Li 0.261 0.522 0.983
Li 0.916 0.175 0.981
Cr 0.991 0.837 0.752
Cr 0.661 0.506 0.752
Ga 0.474 0.835 0.340
Ga 0.536 0.853 0.157
Cu 0.371 0.160 0.631
Cu 0.801 0.159 0.413
Cl 0.383 0.507 0.641
Cl 0.608 0.220 0.868
Cl 0.248 0.859 0.867
Cl 0.720 0.807 0.645
Cl 0.019 0.144 0.639
Cl 0.229 0.180 0.087
Cl 0.934 0.535 0.862
Cl 0.789 0.517 0.409
Cl 0.136 0.806 0.401
Cl 0.889 0.851 0.097
Cl 0.560 0.517 0.094
Cl 0.438 0.160 0.422
Li has 6 Cl at 2.47–2.70 Å; Cr has 6 Cl at 2.38–2.84 Å; Ga has 3 Cl at 2.25–2.28 Å; Cu has 3 Cl at 2.21–2.27 Å.
By those neighbours, the Li polyhedra share edges with one another and form sheets; the Cr polyhedra share edges with one another and form sheets; no two Ga share an anion; no two Cu share an anion. All the bonds between cations and anions together form sheets.

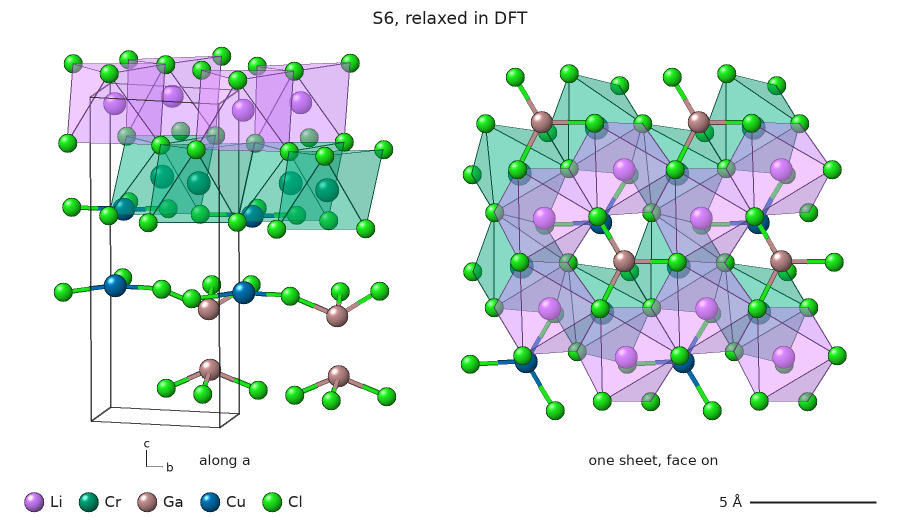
S6, relaxed in DFT, seen along a (left) and as one sheet, face on (right), with its conventional cell outlined. Polyhedra are drawn round Li and Cr.

Volume 22.43 Å³/atom. Energy +2.2 meV/atom above DFT's lowest, where the learned potential had +1.1 above its own lowest of these.
On the final k-mesh, 4×4×2, the largest force is 0.016 eV/Å.
The gap is 1.06 eV, and the smallest direct one 1.10 eV.
The valence top lies at Γ in the up spin, and is 61% Cr d, 21% Cu d and 17% Cl p. Its inverse masses along x, y and z are 0.36, 0.66 and 0.03 per electron mass.
The conduction bottom lies at Z in the up spin, and is 84% Cr d and 12% Cl p. Its inverse masses along x, y and z are 0.40, -0.03 and 0.02 per electron mass.
The net moment's size is 8.00 μB for the 20 atoms, with Cr 3.41 in the atoms' spheres.
The relaxation and the bands in r²SCAN+rVV10 took 7004 s on 16 CPU cores (AMD EPYC).
The bands nearest the valence top, in eV from it, for the up spin:
Γ: -1.16 -1.06 -1.02 -0.95 -0.93 -0.90 -0.11 0.00 1.10 1.25 1.83 2.96 3.40 3.53 3.67 4.46
X: -1.16 -1.06 -1.02 -0.95 -0.93 -0.90 -0.11 0.00 1.10 1.25 1.77 3.17 3.38 3.52 3.55 4.43
Y: -1.22 -1.13 -1.07 -1.01 -0.90 -0.78 -0.16 -0.14 1.06 1.15 2.24 3.02 3.22 3.83 4.32 4.43
Z: -1.22 -1.13 -1.08 -1.01 -0.90 -0.78 -0.17 -0.14 1.06 1.14 2.28 2.95 3.28 3.84 4.27 4.45
R: -1.16 -1.12 -1.05 -1.00 -0.94 -0.74 -0.23 -0.06 1.07 1.15 2.27 3.04 3.15 3.97 4.30 4.45
T: -1.16 -1.12 -1.05 -1.00 -0.94 -0.74 -0.23 -0.07 1.07 1.15 2.29 3.05 3.15 3.94 4.39 4.42
U: -1.22 -1.13 -1.07 -1.02 -0.90 -0.78 -0.17 -0.13 1.05 1.15 2.26 2.97 3.28 3.86 4.19 4.52
V: -1.23 -1.13 -1.07 -1.02 -0.90 -0.78 -0.16 -0.14 1.06 1.14 2.28 2.98 3.23 3.84 4.37 4.44
0.5 of the way from Γ to X: -1.16 -1.06 -1.02 -0.95 -0.93 -0.90 -0.11 0.00 1.10 1.25 1.80 3.05 3.40 3.54 3.61 4.45
0.5 of the way from Y to Γ: -1.17 -1.11 -1.05 -1.00 -0.90 -0.84 -0.16 -0.10 1.09 1.18 2.13 3.09 3.28 3.86 4.08 4.42
0.5 of the way from Γ to Z: -1.12 -1.11 -1.08 -1.01 -0.90 -0.84 -0.15 -0.10 1.09 1.18 2.15 3.04 3.31 3.90 4.06 4.44
0.5 of the way from R to Γ: -1.16 -1.11 -1.05 -1.02 -0.91 -0.83 -0.16 -0.04 1.06 1.14 2.15 3.02 3.38 3.89 4.15 4.48
0.5 of the way from Γ to T: -1.16 -1.11 -1.05 -1.02 -0.91 -0.83 -0.16 -0.04 1.06 1.14 2.16 3.01 3.37 3.87 4.15 4.48
0.5 of the way from U to Γ: -1.13 -1.11 -1.08 -1.01 -0.90 -0.84 -0.15 -0.10 1.09 1.18 2.14 3.06 3.34 3.91 4.06 4.43
0.5 of the way from Γ to V: -1.17 -1.12 -1.05 -1.01 -0.90 -0.84 -0.15 -0.10 1.10 1.18 2.13 3.11 3.26 3.85 4.07 4.42
The bands nearest the valence top, in eV from it, for the down spin:
Γ: -1.52 -1.36 -1.31 -1.10 -1.00 -0.97 -0.92 -0.86 1.82 2.69 3.01 3.02 3.14 3.16 3.19 3.27
X: -1.52 -1.36 -1.31 -1.10 -1.00 -0.97 -0.92 -0.86 1.76 2.71 3.02 3.12 3.15 3.18 3.20 3.29
Y: -1.47 -1.33 -1.32 -1.28 -1.14 -1.09 -1.03 -0.92 2.23 2.52 2.70 2.93 3.02 3.06 3.17 3.24
Z: -1.46 -1.37 -1.34 -1.24 -1.14 -1.09 -1.03 -0.92 2.23 2.49 2.69 2.91 3.01 3.06 3.17 3.26
R: -1.52 -1.36 -1.33 -1.27 -1.10 -1.04 -1.00 -0.94 2.20 2.38 2.84 2.92 3.05 3.13 3.17 3.28
T: -1.52 -1.36 -1.33 -1.27 -1.11 -1.04 -1.00 -0.94 2.21 2.35 2.84 2.97 3.04 3.08 3.18 3.29
U: -1.45 -1.37 -1.35 -1.24 -1.14 -1.09 -1.04 -0.92 2.25 2.51 2.69 2.93 3.01 3.02 3.13 3.23
V: -1.47 -1.33 -1.32 -1.28 -1.14 -1.09 -1.04 -0.92 2.25 2.50 2.67 2.88 3.00 3.05 3.15 3.26
0.5 of the way from Γ to X: -1.52 -1.36 -1.31 -1.10 -1.00 -0.97 -0.92 -0.86 1.79 2.70 3.02 3.07 3.15 3.16 3.20 3.27
0.5 of the way from Y to Γ: -1.50 -1.35 -1.31 -1.17 -1.10 -1.05 -0.98 -0.92 2.10 2.70 2.81 2.99 3.08 3.13 3.19 3.25
0.5 of the way from Γ to Z: -1.48 -1.37 -1.32 -1.13 -1.10 -1.07 -0.99 -0.92 2.12 2.69 2.79 3.01 3.05 3.13 3.17 3.23
0.5 of the way from R to Γ: -1.52 -1.36 -1.32 -1.16 -1.09 -1.03 -0.98 -0.93 2.12 2.62 2.91 2.97 3.05 3.12 3.21 3.25
0.5 of the way from Γ to T: -1.52 -1.36 -1.32 -1.16 -1.09 -1.03 -0.98 -0.93 2.12 2.61 2.90 2.96 3.04 3.15 3.20 3.23
0.5 of the way from U to Γ: -1.48 -1.36 -1.32 -1.13 -1.10 -1.07 -0.99 -0.92 2.12 2.71 2.79 3.02 3.06 3.11 3.17 3.25
0.5 of the way from Γ to V: -1.50 -1.35 -1.31 -1.16 -1.10 -1.05 -0.98 -0.92 2.10 2.69 2.81 3.02 3.07 3.15 3.17 3.25
The density of states per eV and atom, smeared by 0.1 eV, against the energy in eV from the valence top. An orbital's share counts only what lies in the atoms' spheres. Energies with no states are left out. Columns: total, Cl p, Cr d, Cu d, Ga s, up, down.
-7.8: 0.07 0.02 0.00 0.00 0.02 0.04 0.04
-7.6: 0.39 0.09 0.00 0.00 0.09 0.19 0.19
-7.4: 0.05 0.01 0.00 0.00 0.01 0.02 0.02
-7.0: 0.02 0.01 0.00 0.00 0.00 0.02 0.00
-6.8: 0.20 0.06 0.01 0.00 0.00 0.17 0.03
-6.6: 0.45 0.13 0.01 0.01 0.00 0.25 0.20
-6.4: 0.54 0.16 0.01 0.01 0.00 0.26 0.28
-6.2: 0.52 0.16 0.01 0.01 0.00 0.24 0.27
-6.0: 0.79 0.25 0.01 0.01 0.00 0.41 0.38
-5.8: 1.02 0.32 0.01 0.02 0.00 0.52 0.50
-5.6: 0.96 0.31 0.02 0.02 0.00 0.50 0.46
-5.4: 0.94 0.31 0.02 0.03 0.00 0.48 0.47
-5.2: 1.02 0.34 0.03 0.04 0.00 0.54 0.48
-5.0: 1.09 0.37 0.03 0.04 0.00 0.54 0.55
-4.8: 1.14 0.40 0.03 0.04 0.00 0.57 0.58
-4.6: 1.25 0.45 0.03 0.04 0.00 0.64 0.61
-4.4: 1.33 0.49 0.02 0.05 0.00 0.67 0.66
-4.2: 1.38 0.52 0.02 0.04 0.00 0.66 0.72
-4.0: 1.33 0.52 0.02 0.04 0.00 0.64 0.69
-3.8: 1.30 0.52 0.02 0.02 0.00 0.63 0.66
-3.6: 0.98 0.41 0.01 0.01 0.00 0.47 0.52
-3.4: 0.67 0.28 0.01 0.01 0.00 0.28 0.39
-3.2: 0.08 0.04 0.00 0.00 0.00 0.02 0.06
-2.8: 0.11 0.03 0.00 0.01 0.01 0.06 0.05
-2.6: 0.36 0.09 0.00 0.03 0.04 0.17 0.19
-2.4: 0.03 0.01 0.00 0.00 0.00 0.01 0.02
-2.2: 0.01 0.00 0.01 0.00 0.00 0.01 0.00
-2.0: 0.20 0.01 0.13 0.02 0.00 0.20 0.00
-1.8: 0.42 0.01 0.21 0.14 0.00 0.36 0.06
-1.6: 1.30 0.03 0.16 0.96 0.00 0.79 0.52
-1.4: 1.30 0.04 0.20 0.91 0.00 0.75 0.55
-1.2: 1.44 0.06 0.25 0.93 0.00 0.87 0.57
-1.0: 1.32 0.08 0.16 0.89 0.00 0.67 0.66
-0.8: 0.47 0.03 0.10 0.27 0.00 0.34 0.14
-0.6: 0.03 0.00 0.01 0.01 0.00 0.03 0.00
-0.4: 0.02 0.00 0.01 0.00 0.00 0.02 0.00
-0.2: 0.29 0.03 0.19 0.02 0.00 0.29 0.00
0.0: 0.18 0.02 0.12 0.01 0.00 0.18 0.00
0.2: 0.01 0.00 0.00 0.00 0.00 0.01 0.00
0.8: 0.01 0.00 0.00 0.00 0.00 0.01 0.00
1.0: 0.20 0.02 0.14 0.00 0.00 0.20 0.00
1.2: 0.27 0.03 0.19 0.00 0.00 0.27 0.00
1.4: 0.02 0.00 0.01 0.00 0.00 0.02 0.00
1.8: 0.03 0.00 0.00 0.00 0.02 0.01 0.01
2.0: 0.10 0.02 0.00 0.00 0.08 0.04 0.06
2.2: 0.33 0.05 0.01 0.01 0.25 0.16 0.16
2.4: 0.13 0.01 0.04 0.00 0.04 0.03 0.10
2.6: 0.20 0.01 0.11 0.00 0.00 0.00 0.20
2.8: 0.33 0.01 0.17 0.00 0.00 0.02 0.31
3.0: 0.66 0.03 0.23 0.01 0.01 0.18 0.48
3.2: 0.86 0.05 0.35 0.01 0.01 0.20 0.66
3.4: 0.56 0.03 0.25 0.00 0.00 0.10 0.46
3.6: 0.39 0.01 0.23 0.00 0.00 0.03 0.37
3.8: 0.40 0.03 0.12 0.00 0.07 0.14 0.26
4.0: 0.46 0.03 0.11 0.00 0.09 0.17 0.30
4.2: 0.34 0.02 0.09 0.00 0.02 0.13 0.21
4.4: 0.43 0.04 0.02 0.01 0.05 0.21 0.22
4.6: 0.36 0.03 0.01 0.01 0.03 0.18 0.19
4.8: 0.27 0.02 0.01 0.00 0.01 0.14 0.12
5.0: 0.27 0.02 0.01 0.00 0.01 0.15 0.12
5.2: 0.36 0.02 0.01 0.00 0.01 0.27 0.09
5.4: 0.50 0.03 0.01 0.00 0.01 0.29 0.20
5.6: 0.52 0.03 0.01 0.01 0.01 0.30 0.22
5.8: 0.61 0.03 0.01 0.01 0.02 0.30 0.31
6.0: 0.61 0.03 0.01 0.01 0.02 0.27 0.34
6.2: 0.59 0.03 0.01 0.01 0.01 0.29 0.30
6.4: 0.59 0.03 0.01 0.00 0.01 0.27 0.32

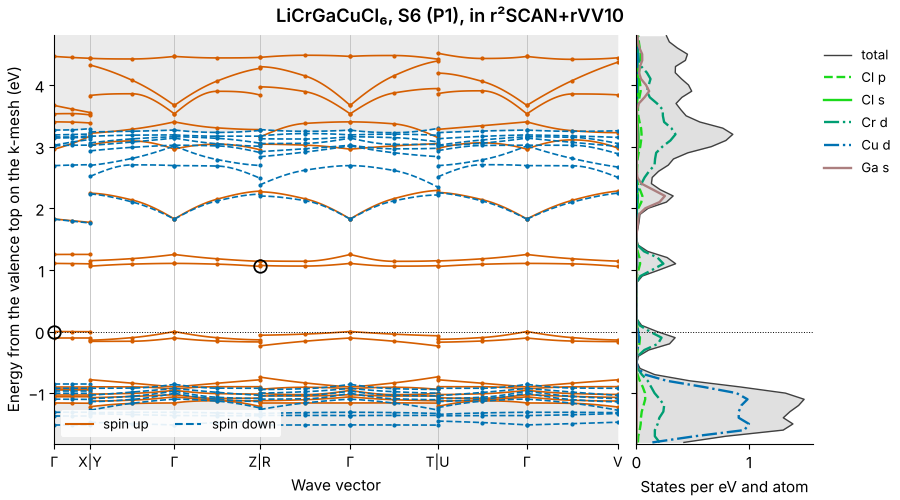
Bands and density of states of S6, in its cell of 20 atoms. The gap is 1.06 eV and indirect. The valence top lies at Γ with most weight on Cr d, and the conduction bottom at Z with most on Cr d. Dots are calculated levels and lines join them in order of energy; only 16 bands round the valence top were kept for each spin, and any others lie in the grey areas. Rings mark the band edges.

S668, an ordered state, has 20 atoms in the cell that was calculated.
Relaxed:
P-1; a 6.199, b 6.247, c 13.318, α 87.7, β 77.7, γ 62.0
Li 2i 0.812 0.337 0.016
Cr 2i 0.992 0.269 0.765
Ga 2i 0.553 0.461 0.408
Cu 2i 0.557 0.984 0.897
Cl 2i 0.789 0.680 0.117
Cl 2i 0.919 0.992 0.882
Cl 2i 0.419 0.380 0.110
Cl 2i 0.064 0.554 0.655
Cl 2i 0.267 0.777 0.337
Cl 2i 0.408 0.882 0.652
Li has 6 Cl at 2.39–2.67 Å; Cr has 6 Cl at 2.40–2.75 Å; Ga has 3 Cl at 2.21–2.30 Å; Cu has 3 Cl at 2.20–2.24 Å.
By those neighbours, the Li polyhedra share edges with one another and form sheets; no two Cr share an anion; no two Ga share an anion; no two Cu share an anion. All the bonds between cations and anions together form sheets.
Volume 22.19 Å³/atom. Energy +11.3 meV/atom above DFT's lowest, where the learned potential had +17.4 above its own lowest of these.
On the final k-mesh, 5×4×2, the largest force is 0.009 eV/Å.
The gap is 0.79 eV, and the smallest direct one 0.87 eV.
The valence top lies at Y in the up spin, and is 79% Cr d, 13% Cl p and 5% Cu d. Its inverse masses along x, y and z are 0.28, 0.46 and 0.64 per electron mass.
The conduction bottom lies at Z in the up spin, and is 81% Cr d, 9% Cl p and 5% Ga s. Its inverse masses along x, y and z are 0.65, 0.14 and 0.63 per electron mass.
The net moment's size is 8.00 μB for the 20 atoms, with Cr 3.41 in the atoms' spheres.
The relaxation and the bands in r²SCAN+rVV10 took 5167 s on 16 CPU cores (AMD EPYC).

S7, an ordered state, has 20 atoms in the cell that was calculated.
Its relaxation, from the learned potential's structure, with the volume in Å³/atom, the pressure in GPa, the largest force in eV/Å and the energy in meV/atom above the last step's:
22.630 -0.18 0.352 +2.51
22.180 +0.30 0.351 +2.44
22.309 +0.17 0.077 +0.26
22.406 +0.04 0.050 +0.18
22.340 +0.05 0.045 +0.07
22.329 +0.12 0.013 0.00
Relaxed:
P1; a 6.198, b 6.261, c 13.367, α 100.2, β 92.0, γ 118.0
Li 0.107 0.534 0.997
Li 0.763 0.881 0.995
Cr 0.006 0.062 0.763
Cr 0.339 0.734 0.766
Ga 0.613 0.459 0.352
Ga 0.505 0.312 0.170
Cu 0.600 0.307 0.637
Cu 0.984 0.187 0.459
Cl 0.605 0.670 0.655
Cl 0.396 0.506 0.879
Cl 0.760 0.151 0.877
Cl 0.263 0.962 0.656
Cl 0.957 0.294 0.644
Cl 0.799 0.594 0.095
Cl 0.072 0.821 0.873
Cl 0.627 0.826 0.405
Cl 0.983 0.521 0.413
Cl 0.140 0.269 0.108
Cl 0.475 0.940 0.106
Cl 0.351 0.193 0.442
Li has 6 Cl at 2.48–2.73 Å; Cr has 6 Cl at 2.37–2.81 Å; Ga has 3 Cl at 2.24–2.28 Å; Cu has 3 or 4 Cl at 2.23–2.47 Å.
By those neighbours, the Li polyhedra share edges with one another and form sheets; the Cr polyhedra share edges with one another and form sheets; no two Ga share an anion; the Cu polyhedra share corners with one another and form isolated groups. All the bonds between cations and anions together form sheets.

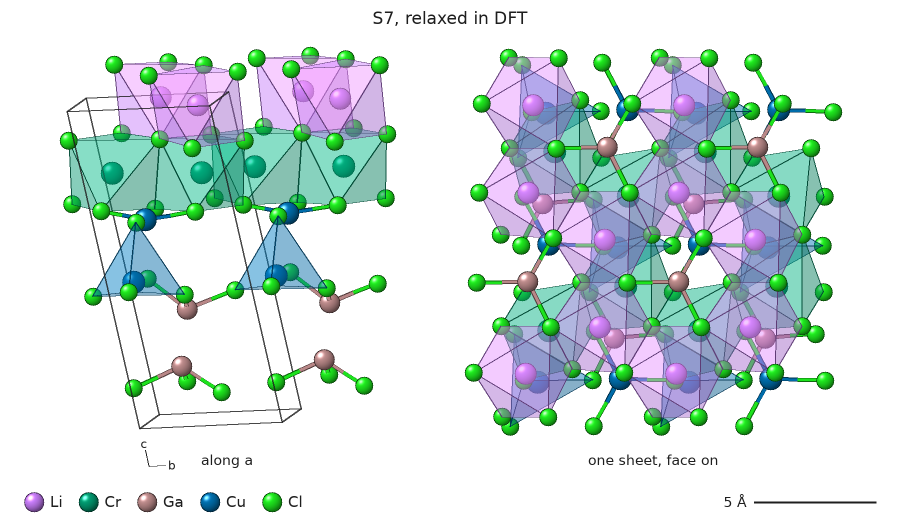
S7, relaxed in DFT, seen along a (left) and as one sheet, face on (right), with its conventional cell outlined. Polyhedra are drawn round Li, Cr and Cu where four to nine neighbours enclose it.

Volume 22.33 Å³/atom. Energy +1.9 meV/atom above DFT's lowest, where the learned potential had +1.1 above its own lowest of these.
On the final k-mesh, 4×4×2, the largest force is 0.012 eV/Å.
The gap is 1.01 eV, and the smallest direct one 1.06 eV.
The valence top lies at Γ in the up spin, and is 68% Cr d, 16% Cu d and 15% Cl p. Its inverse masses along x, y and z are 0.20, 0.47 and 0.00 per electron mass.
The conduction bottom lies at Y in the up spin, and is 84% Cr d and 12% Cl p. Its inverse masses along x, y and z are 0.41, 0.00 and 0.01 per electron mass.
The net moment's size is 8.00 μB for the 20 atoms, with Cr 3.41 in the atoms' spheres.
The relaxation and the bands in r²SCAN+rVV10 took 5947 s on 16 CPU cores (AMD EPYC).
The bands nearest the valence top, in eV from it, for the up spin:
Γ: -1.03 -0.99 -0.93 -0.68 -0.66 -0.64 -0.15 0.00 1.09 1.27 2.12 3.11 3.63 3.76 3.91 4.70
X: -1.02 -0.99 -0.92 -0.68 -0.65 -0.63 -0.15 0.00 1.09 1.27 2.04 3.34 3.63 3.69 3.77 4.59
Y: -1.01 -0.89 -0.87 -0.82 -0.70 -0.68 -0.23 -0.08 1.01 1.19 2.48 3.36 3.46 4.08 4.39 4.81
Z: -1.02 -0.97 -0.83 -0.79 -0.75 -0.63 -0.21 -0.10 1.05 1.17 2.49 3.31 3.55 4.10 4.38 4.67
R: -1.05 -0.93 -0.80 -0.76 -0.71 -0.70 -0.28 -0.06 1.05 1.18 2.49 3.34 3.52 4.15 4.28 4.79
T: -1.05 -0.93 -0.80 -0.75 -0.72 -0.70 -0.28 -0.06 1.05 1.19 2.50 3.34 3.50 4.04 4.36 4.78
U: -1.02 -0.98 -0.83 -0.79 -0.75 -0.63 -0.21 -0.10 1.05 1.18 2.47 3.32 3.52 4.11 4.38 4.55
V: -1.02 -0.90 -0.87 -0.82 -0.69 -0.68 -0.23 -0.08 1.01 1.18 2.51 3.31 3.49 4.12 4.39 4.81
0.5 of the way from Γ to X: -1.03 -0.99 -0.93 -0.68 -0.66 -0.63 -0.15 0.00 1.09 1.27 2.08 3.21 3.62 3.73 3.85 4.64
0.5 of the way from Y to Γ: -1.02 -0.93 -0.87 -0.76 -0.70 -0.67 -0.22 -0.06 1.06 1.21 2.39 3.33 3.56 3.97 4.25 4.94
0.5 of the way from Γ to Z: -1.02 -0.95 -0.85 -0.74 -0.72 -0.64 -0.21 -0.08 1.08 1.22 2.38 3.32 3.49 4.00 4.29 4.76
0.5 of the way from R to Γ: -1.03 -0.93 -0.86 -0.75 -0.71 -0.67 -0.21 -0.03 1.04 1.17 2.42 3.29 3.67 3.97 4.31 4.88
0.5 of the way from Γ to T: -1.02 -0.93 -0.85 -0.75 -0.71 -0.67 -0.21 -0.03 1.03 1.18 2.41 3.31 3.65 3.95 4.30 4.93
0.5 of the way from U to Γ: -1.02 -0.95 -0.85 -0.74 -0.72 -0.64 -0.21 -0.07 1.08 1.22 2.38 3.34 3.51 3.99 4.28 4.78
0.5 of the way from Γ to V: -1.03 -0.92 -0.87 -0.76 -0.70 -0.67 -0.21 -0.06 1.06 1.22 2.38 3.32 3.57 3.96 4.25 4.96
The bands nearest the valence top, in eV from it, for the down spin:
Γ: -1.32 -1.10 -1.04 -0.95 -0.87 -0.70 -0.65 -0.63 2.12 2.69 3.03 3.06 3.14 3.19 3.26 3.29
X: -1.32 -1.10 -1.04 -0.95 -0.87 -0.69 -0.65 -0.62 2.02 2.71 3.02 3.10 3.15 3.19 3.29 3.31
Y: -1.25 -1.16 -1.07 -1.00 -0.92 -0.82 -0.76 -0.68 2.41 2.57 2.67 2.89 3.01 3.16 3.25 3.41
Z: -1.32 -1.09 -1.07 -1.02 -0.97 -0.80 -0.76 -0.69 2.43 2.51 2.71 2.96 3.03 3.11 3.25 3.35
R: -1.25 -1.15 -1.11 -1.03 -0.91 -0.78 -0.77 -0.69 2.29 2.48 2.83 2.99 3.09 3.16 3.28 3.37
T: -1.25 -1.15 -1.11 -1.02 -0.91 -0.78 -0.77 -0.69 2.24 2.52 2.83 2.98 3.08 3.18 3.33 3.39
U: -1.32 -1.09 -1.08 -1.02 -0.97 -0.80 -0.76 -0.69 2.44 2.49 2.71 2.92 3.03 3.14 3.25 3.36
V: -1.25 -1.16 -1.07 -1.00 -0.92 -0.82 -0.77 -0.69 2.47 2.51 2.68 2.92 3.01 3.14 3.24 3.35
0.5 of the way from Γ to X: -1.32 -1.10 -1.04 -0.95 -0.87 -0.69 -0.65 -0.63 2.07 2.70 3.03 3.08 3.14 3.19 3.29 3.31
0.5 of the way from Y to Γ: -1.29 -1.11 -1.06 -0.96 -0.94 -0.77 -0.71 -0.67 2.36 2.68 2.81 3.00 3.06 3.15 3.24 3.39
0.5 of the way from Γ to Z: -1.32 -1.07 -1.05 -1.00 -0.94 -0.74 -0.73 -0.67 2.33 2.73 2.81 3.02 3.08 3.15 3.26 3.33
0.5 of the way from R to Γ: -1.30 -1.12 -1.08 -0.96 -0.94 -0.76 -0.72 -0.68 2.39 2.62 2.92 2.96 3.07 3.18 3.23 3.30
0.5 of the way from Γ to T: -1.29 -1.12 -1.08 -0.95 -0.94 -0.76 -0.72 -0.68 2.34 2.66 2.92 2.96 3.06 3.19 3.24 3.31
0.5 of the way from U to Γ: -1.32 -1.07 -1.05 -1.00 -0.94 -0.74 -0.73 -0.67 2.34 2.71 2.82 3.02 3.07 3.15 3.25 3.37
0.5 of the way from Γ to V: -1.29 -1.11 -1.07 -0.96 -0.94 -0.77 -0.71 -0.67 2.35 2.71 2.79 3.00 3.07 3.15 3.25 3.35
The density of states per eV and atom, smeared by 0.1 eV, against the energy in eV from the valence top. An orbital's share counts only what lies in the atoms' spheres. Energies with no states are left out. Columns: total, Cl p, Cr d, Cu d, Ga s, up, down.
-7.6: 0.03 0.01 0.00 0.00 0.01 0.02 0.01
-7.4: 0.36 0.09 0.00 0.00 0.08 0.18 0.18
-7.2: 0.11 0.03 0.00 0.00 0.02 0.05 0.06
-7.0: 0.03 0.01 0.00 0.00 0.00 0.03 0.00
-6.8: 0.21 0.06 0.01 0.00 0.00 0.18 0.03
-6.6: 0.41 0.12 0.01 0.01 0.00 0.23 0.17
-6.4: 0.36 0.11 0.01 0.01 0.00 0.16 0.21
-6.2: 0.52 0.16 0.01 0.01 0.00 0.24 0.27
-6.0: 0.60 0.18 0.01 0.01 0.00 0.31 0.28
-5.8: 0.88 0.28 0.01 0.01 0.00 0.47 0.42
-5.6: 1.06 0.34 0.02 0.02 0.00 0.54 0.52
-5.4: 0.99 0.32 0.02 0.03 0.00 0.51 0.48
-5.2: 0.96 0.32 0.03 0.03 0.00 0.48 0.48
-5.0: 0.99 0.33 0.03 0.03 0.00 0.51 0.47
-4.8: 1.06 0.37 0.03 0.04 0.00 0.52 0.55
-4.6: 1.16 0.41 0.03 0.04 0.00 0.59 0.57
-4.4: 1.15 0.42 0.02 0.03 0.00 0.57 0.58
-4.2: 1.29 0.48 0.02 0.04 0.00 0.63 0.66
-4.0: 1.25 0.48 0.02 0.04 0.00 0.60 0.65
-3.8: 1.28 0.50 0.02 0.04 0.00 0.64 0.64
-3.6: 1.40 0.57 0.01 0.03 0.00 0.69 0.72
-3.4: 1.06 0.44 0.01 0.02 0.00 0.49 0.57
-3.2: 0.33 0.14 0.00 0.00 0.00 0.12 0.21
-3.0: 0.01 0.01 0.00 0.00 0.00 0.00 0.01
-2.6: 0.06 0.01 0.00 0.00 0.01 0.04 0.02
-2.4: 0.38 0.09 0.00 0.03 0.05 0.19 0.19
-2.2: 0.08 0.02 0.01 0.01 0.01 0.03 0.04
-2.0: 0.18 0.01 0.12 0.02 0.00 0.18 0.00
-1.8: 0.30 0.01 0.21 0.03 0.00 0.30 0.00
-1.6: 0.41 0.01 0.18 0.16 0.00 0.36 0.05
-1.4: 1.17 0.02 0.22 0.81 0.00 0.69 0.48
-1.2: 1.20 0.03 0.22 0.82 0.00 0.72 0.48
-1.0: 1.34 0.06 0.15 0.96 0.00 0.71 0.64
-0.8: 1.26 0.07 0.10 0.90 0.00 0.68 0.57
-0.6: 0.60 0.04 0.03 0.45 0.00 0.33 0.27
-0.4: 0.06 0.01 0.03 0.02 0.00 0.05 0.01
-0.2: 0.27 0.02 0.17 0.03 0.00 0.27 0.00
0.0: 0.18 0.02 0.12 0.01 0.00 0.18 0.00
0.2: 0.01 0.00 0.00 0.00 0.00 0.01 0.00
0.8: 0.01 0.00 0.01 0.00 0.00 0.01 0.00
1.0: 0.20 0.02 0.14 0.00 0.00 0.20 0.00
1.2: 0.26 0.03 0.18 0.00 0.00 0.26 0.00
1.4: 0.03 0.00 0.02 0.00 0.00 0.03 0.00
2.0: 0.02 0.00 0.00 0.00 0.01 0.01 0.01
2.2: 0.09 0.01 0.01 0.00 0.05 0.03 0.06
2.4: 0.40 0.05 0.05 0.01 0.25 0.17 0.23
2.6: 0.28 0.02 0.11 0.00 0.07 0.05 0.23
2.8: 0.29 0.01 0.17 0.00 0.01 0.00 0.29
3.0: 0.39 0.01 0.24 0.00 0.00 0.00 0.38
3.2: 0.61 0.03 0.32 0.00 0.01 0.09 0.52
3.4: 0.77 0.04 0.25 0.00 0.01 0.25 0.53
3.6: 0.65 0.03 0.24 0.00 0.00 0.15 0.50
3.8: 0.29 0.02 0.12 0.00 0.00 0.06 0.23
4.0: 0.33 0.02 0.10 0.00 0.04 0.13 0.20
4.2: 0.50 0.04 0.09 0.01 0.11 0.21 0.29
4.4: 0.24 0.02 0.02 0.00 0.04 0.11 0.13
4.6: 0.18 0.02 0.02 0.00 0.01 0.06 0.12
4.8: 0.30 0.02 0.01 0.00 0.02 0.19 0.11
5.0: 0.43 0.03 0.01 0.01 0.04 0.26 0.17
5.2: 0.43 0.03 0.01 0.00 0.01 0.27 0.16
5.4: 0.36 0.02 0.01 0.00 0.01 0.23 0.13
5.6: 0.52 0.03 0.01 0.01 0.02 0.30 0.23
5.8: 0.54 0.03 0.01 0.01 0.02 0.28 0.27
6.0: 0.60 0.03 0.01 0.01 0.03 0.28 0.32
6.2: 0.57 0.03 0.01 0.01 0.02 0.27 0.30
6.4: 0.68 0.04 0.01 0.01 0.03 0.31 0.36
6.6: 0.62 0.04 0.01 0.01 0.02 0.30 0.32

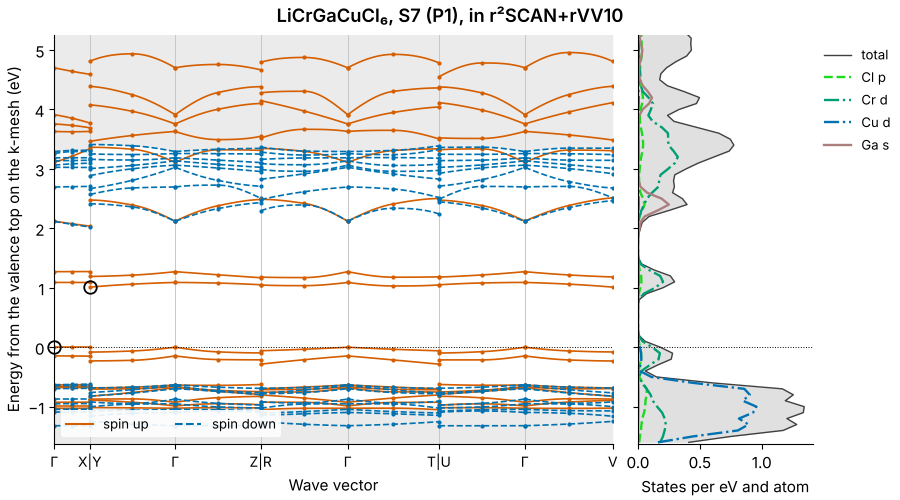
Bands and density of states of S7, in its cell of 20 atoms. The gap is 1.01 eV and indirect. The valence top lies at Γ with most weight on Cr d, and the conduction bottom at Y with most on Cr d. Dots are calculated levels and lines join them in order of energy; only 16 bands round the valence top were kept for each spin, and any others lie in the grey areas. Rings mark the band edges.

S74, an ordered state of polymorph S11, has 60 atoms in the cell that was calculated.
Relaxed:
P1; a 10.676, b 10.935, c 13.619, α 74.7, β 86.9, γ 62.0
Li 0.010 0.549 0.985
Li 0.994 0.893 0.979
Li 0.675 0.214 0.983
Li 0.664 0.546 0.982
Li 0.358 0.091 0.463
Li 0.322 0.217 0.988
Cr 0.205 0.512 0.753
Cr 0.866 0.847 0.755
Cr 0.868 0.182 0.748
Cr 0.537 0.509 0.755
Cr 0.538 0.842 0.751
Cr 0.199 0.177 0.758
Ga 0.348 0.480 0.336
Ga 0.349 0.505 0.156
Ga 0.013 0.140 0.339
Ga 0.013 0.164 0.159
Ga 0.688 0.805 0.339
Ga 0.691 0.829 0.159
Cu 0.191 0.877 0.614
Cu 0.026 0.761 0.461
Cu 0.861 0.548 0.611
Cu 0.690 0.432 0.455
Cu 0.376 0.857 0.990
Cu 0.526 0.218 0.606
Cl 0.630 0.650 0.644
Cl 0.077 0.716 0.866
Cl 0.441 0.710 0.864
Cl 0.320 0.632 0.645
Cl 0.993 0.652 0.632
Cl 0.241 0.747 0.074
Cl 0.756 0.718 0.863
Cl 0.131 0.568 0.394
Cl 0.456 0.583 0.395
Cl 0.235 0.407 0.097
Cl 0.903 0.739 0.093
Cl 0.137 0.902 0.433
Cl 0.298 0.311 0.650
Cl 0.746 0.381 0.867
Cl 0.104 0.385 0.868
Cl 0.986 0.302 0.644
Cl 0.657 0.323 0.628
Cl 0.899 0.406 0.082
Cl 0.427 0.380 0.862
Cl 0.796 0.232 0.396
Cl 0.122 0.244 0.394
Cl 0.899 0.068 0.098
Cl 0.565 0.404 0.096
Cl 0.806 0.568 0.432
Cl 0.959 0.985 0.644
Cl 0.404 0.039 0.877
Cl 0.766 0.054 0.863
Cl 0.649 0.970 0.646
Cl 0.322 0.982 0.637
Cl 0.567 0.069 0.080
Cl 0.081 0.054 0.860
Cl 0.468 0.897 0.388
Cl 0.791 0.909 0.399
Cl 0.579 0.723 0.105
Cl 0.229 0.070 0.101
Cl 0.469 0.244 0.429
Li has 4 or 6 Cl at 2.35–2.77 Å; Cr has 5 or 6 Cl at 2.36–2.83 Å (uncounted ones from 2.84); Ga has 3 Cl at 2.22–2.31 Å; Cu has 4 Cl at 2.25–2.51 Å.
By those neighbours, the Li polyhedra share edges with one another and form isolated groups and sheets; the Cr polyhedra share corners and edges with one another and form sheets; no two Ga share an anion; the Cu polyhedra share corners with one another and form isolated groups. All the bonds between cations and anions together form sheets.
Volume 22.48 Å³/atom. Energy +4.7 meV/atom above DFT's lowest, where the learned potential had +5.1 above its own lowest of these.
On the final k-mesh, 3×3×2, the largest force is 0.028 eV/Å.
The gap is 1.01 eV, and the smallest direct one 1.02 eV.
The valence top lies at k = (0.333, 0.000, 0.000) in the calculated cell's axes in the up spin, and is 72% Cr d, 16% Cu d and 11% Cl p. Its inverse masses along x, y and z are 0.05, 0.09 and 0.03 per electron mass.
The conduction bottom lies at k = (0.333, 0.333, 0.500) in the calculated cell's axes in the up spin, and is 84% Cr d and 12% Cl p. Its inverse masses along x, y and z are 0.17, 0.04 and 0.06 per electron mass.
The net moment's size is 24.00 μB for the 60 atoms, with Cr 3.41 to 3.42 in the atoms' spheres.
The relaxation and the bands in r²SCAN+rVV10 took 17244 s on 60 CPU cores (AMD EPYC), not counting earlier runs of it.

S981, an ordered state, has 20 atoms in the cell that was calculated.
Relaxed:
P-1; a 7.212, b 8.438, c 9.375, α 66.0, β 75.8, γ 67.8
Li 2i 0.393 0.362 0.528
Cr 2i 0.055 0.189 0.359
Ga 2i 0.456 0.089 0.081
Cu 2i 0.462 0.447 0.189
Cl 2i 0.475 0.955 0.340
Cl 2i 0.026 0.062 0.636
Cl 2i 0.644 0.275 0.027
Cl 2i 0.674 0.439 0.338
Cl 2i 0.136 0.277 0.074
Cl 2i 0.174 0.423 0.350
Li has 4 Cl at 2.33–2.44 Å; Cr has 5 Cl at 2.36–2.76 Å; Ga has 3 Cl at 2.23–2.27 Å; Cu has 4 Cl at 2.27–2.40 Å.
By those neighbours, the Li polyhedra share edges with one another and form isolated groups; the Cr polyhedra share edges with one another and form isolated groups; no two Ga share an anion; the Cu polyhedra share edges with one another and form isolated groups. All the bonds between cations and anions together form a three-dimensional network.
Volume 23.99 Å³/atom. Energy +24.6 meV/atom above DFT's lowest, where the learned potential had +21.4 above its own lowest of these.
On the final k-mesh, 4×3×3, the largest force is 0.010 eV/Å.
The gap is 1.35 eV, and the smallest direct one 1.36 eV.
The valence top lies at k = (0.000, 0.333, 0.333) in the calculated cell's axes in the up spin, and is 78% Cr d, 11% Cl p and 10% Cu d. Its inverse masses along x, y and z are 0.42, 0.10 and 0.07 per electron mass.
The conduction bottom lies at Y in the up spin, and is 84% Cr d and 13% Cl p. Its inverse masses along x, y and z are 0.10, 0.32 and 0.18 per electron mass.
The net moment's size is 8.00 μB for the 20 atoms, with Cr 3.41 in the atoms' spheres.
The relaxation and the bands in r²SCAN+rVV10 took 12678 s on 16 CPU cores (Intel(R) Xeon(R) Processor).
